# The electronic structure of MnAsTe4F, state by state

The nominal charges in MnAsTe4F are Mn +4, As +5, Te -2 and F -1. A search with a learned interatomic potential found its low states, of which a few were chosen to stand for the rest. The states were relaxed in DFT (VASP 6.6.1, r²SCAN+rVV10, PAW, a cutoff of 600 eV, no spin-orbit coupling and no U), keeping their symmetry. They were picked by the potential's energies, as the lowest states of the close polymorphs and of some unlike ones, so some low states are left out. The relaxations used a coarser k-mesh than the final energies and bands. Spins started parallel, so other magnetic orders weren't tried here. A structure is given by its space group, its conventional cell in Å and degrees, and one atom of each site, with its Wyckoff position and fractional coordinates. Wave vectors and meshes refer to the primitive cell that was calculated, which isn't always the one printed. An atom's neighbours are those within 1.2 times the distance of its nearest, with each distance scaled by the two atoms' covalent radii, and any within the sum of those radii.

S1, an ordered state, has 14 atoms in the cell that was calculated.
Its relaxation, from the learned potential's structure, with the volume in Å³/atom, the pressure in GPa, the largest force in eV/Å and the energy in meV/atom above the last step's:
26.160 +0.98 0.278 +3.30
26.686 +0.60 0.304 +2.29
26.660 0.00 0.039 +0.08
26.615 +0.04 0.009 0.00
Relaxed:
P21/m; a 9.809, b 4.053, c 10.329, α 90.0, β 114.9, γ 90.0
Mn 2e 0.958 0.750 0.353
Te 2e 0.162 0.750 0.913
Te 2e 0.745 0.250 0.625
Te 2e 0.641 0.750 0.303
Te 2e 0.224 0.250 0.159
As 2e 0.580 0.250 0.113
F 2e 0.968 0.250 0.421
Mn has 7 Te/F at 2.13–3.21 Å; As has 3 Te at 2.66–2.71 Å; Te–Te contacts of 2.93–3.10 Å.
By those neighbours, the Mn polyhedra share edges with one another and form chains; the As polyhedra share corners with one another and form chains. All the bonds between cations and anions together form isolated groups and chains.

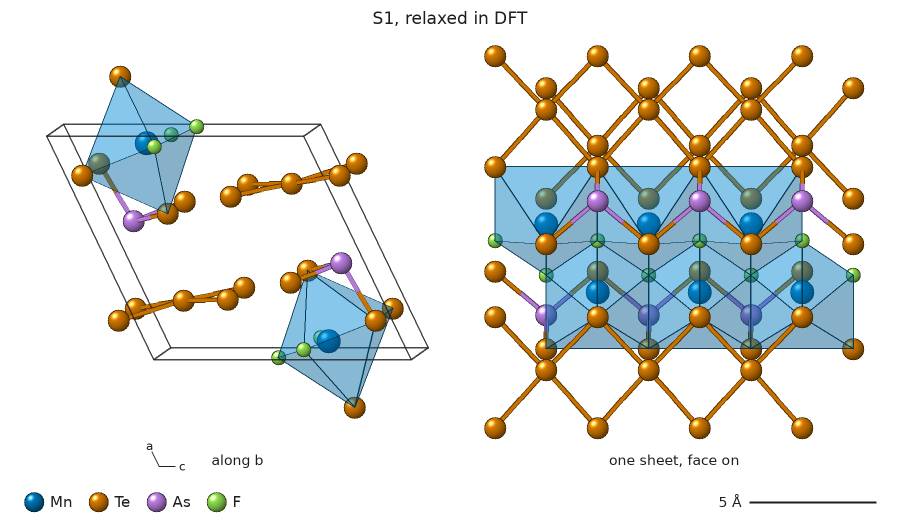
S1, relaxed in DFT, seen along b (left) and as one sheet, face on (right), with its conventional cell outlined. Polyhedra are drawn round Mn.

Volume 26.61 Å³/atom. Energy 0.0 meV/atom above DFT's lowest, where the learned potential had 0.0 above its own lowest of these.
On the final k-mesh, 8×4×4, the largest force is 0.063 eV/Å.
It is a metal, with 0.074 states per eV and atom at the Fermi level (0.055 up and 0.019 down), whose weight in the atoms' spheres is 65% Te p, 13% Mn d, 7% As p, 4% Te s and 3% As s.
The net moment's size is 9.96 μB for the 14 atoms, with F 0.10 and Mn 4.35 in the atoms' spheres.
The relaxation and the bands in r²SCAN+rVV10 took 19.2 CPU core-hours.
The bands nearest the Fermi level, in eV from it, for the up spin:
Γ: -1.70 -1.65 -1.40 -0.99 -0.90 -0.89 -0.85 -0.05 0.50 1.02 1.58 1.69 1.72 1.73 1.83 2.17
Z: -1.80 -1.80 -1.70 -1.70 -1.39 -1.39 -1.03 -1.03 0.89 0.89 1.80 1.80 2.38 2.38 2.79 2.79
D: -1.80 -1.80 -1.47 -1.47 -1.16 -1.16 -0.91 -0.91 0.62 0.62 1.31 1.31 2.48 2.48 2.75 2.75
B: -1.41 -1.31 -1.12 -0.75 -0.67 -0.59 -0.35 -0.21 0.13 0.60 1.21 1.30 1.60 1.88 1.99 2.18
A: -1.81 -1.43 -0.62 -0.62 -0.62 -0.45 -0.41 -0.11 0.06 0.58 1.35 1.35 1.46 1.75 1.90 2.07
E: -1.88 -1.88 -1.29 -1.29 -0.74 -0.74 -0.48 -0.48 0.50 0.50 1.33 1.33 1.93 1.93 2.64 2.64
C_2: -1.80 -1.80 -1.69 -1.69 -0.82 -0.82 -0.43 -0.43 1.02 1.02 1.59 1.59 1.75 1.75 2.72 2.72
Y_2: -1.90 -1.59 -1.07 -1.03 -0.89 -0.78 -0.45 -0.19 0.15 0.96 1.60 1.65 1.68 1.75 1.79 1.92
0.1 of the way from Γ to Z: -1.67 -1.51 -1.25 -1.20 -1.02 -0.76 -0.58 -0.06 0.53 0.74 1.53 1.59 1.74 1.84 2.10 2.21
0.2 of the way from Γ to Z: -1.58 -1.37 -1.24 -1.17 -0.77 -0.60 -0.51 -0.06 0.46 0.53 1.45 1.56 1.63 1.93 2.22 2.70
0.3 of the way from Γ to Z: -1.48 -1.43 -1.24 -1.16 -0.77 -0.47 -0.36 -0.17 0.43 0.59 1.38 1.48 1.82 1.94 2.30 3.04
0.4 of the way from Γ to Z: -1.52 -1.44 -1.43 -1.21 -0.85 -0.52 -0.48 -0.24 0.55 0.85 1.18 1.74 1.85 2.20 2.35 2.95
0.5 of the way from Γ to Z: -1.79 -1.48 -1.45 -1.20 -0.95 -0.86 -0.70 -0.31 0.83 0.84 1.39 1.68 2.10 2.40 2.43 2.89
0.6 of the way from Γ to Z: -1.82 -1.52 -1.52 -1.28 -1.18 -1.07 -0.82 -0.52 0.78 1.10 1.59 1.66 2.23 2.41 2.48 3.03
0.7 of the way from Γ to Z: -1.79 -1.59 -1.56 -1.40 -1.36 -1.24 -0.85 -0.78 0.87 1.07 1.64 1.78 2.18 2.52 2.64 2.96
0.8 of the way from Γ to Z: -1.84 -1.66 -1.63 -1.47 -1.42 -1.36 -1.00 -0.89 0.95 1.02 1.42 2.04 2.32 2.50 2.63 2.89
0.9 of the way from Γ to Z: -1.86 -1.72 -1.68 -1.63 -1.40 -1.37 -1.08 -0.95 0.87 1.00 1.49 2.14 2.29 2.40 2.71 2.84
0.1 of the way from Z to D: -1.80 -1.80 -1.70 -1.70 -1.39 -1.39 -1.02 -1.02 0.90 0.90 1.76 1.76 2.40 2.40 2.80 2.80
0.2 of the way from Z to D: -1.79 -1.79 -1.68 -1.68 -1.40 -1.40 -1.01 -1.01 0.91 0.91 1.67 1.67 2.43 2.43 2.83 2.83
0.3 of the way from Z to D: -1.80 -1.80 -1.65 -1.65 -1.39 -1.39 -1.00 -1.00 0.91 0.91 1.56 1.56 2.45 2.45 2.86 2.86
0.4 of the way from Z to D: -1.83 -1.83 -1.61 -1.61 -1.35 -1.35 -0.98 -0.98 0.88 0.88 1.49 1.49 2.46 2.46 2.87 2.87
0.5 of the way from Z to D: -1.84 -1.84 -1.59 -1.59 -1.27 -1.27 -0.97 -0.97 0.82 0.82 1.44 1.44 2.46 2.46 2.86 2.86
0.6 of the way from Z to D: -1.84 -1.84 -1.57 -1.57 -1.20 -1.20 -0.95 -0.95 0.74 0.74 1.41 1.41 2.46 2.46 2.83 2.83
0.7 of the way from Z to D: -1.83 -1.83 -1.55 -1.55 -1.16 -1.16 -0.94 -0.94 0.67 0.67 1.39 1.39 2.46 2.46 2.80 2.80
0.8 of the way from Z to D: -1.82 -1.82 -1.52 -1.52 -1.14 -1.14 -0.92 -0.92 0.64 0.64 1.35 1.35 2.47 2.47 2.77 2.77
0.9 of the way from Z to D: -1.80 -1.80 -1.49 -1.49 -1.15 -1.15 -0.91 -0.91 0.62 0.62 1.32 1.32 2.47 2.47 2.75 2.75
0.1 of the way from D to B: -1.80 -1.75 -1.50 -1.48 -1.19 -1.11 -0.92 -0.85 0.62 0.66 1.29 1.46 2.25 2.66 2.71 2.81
0.2 of the way from D to B: -1.76 -1.68 -1.61 -1.45 -1.15 -1.11 -0.88 -0.75 0.59 0.84 1.48 1.57 2.09 2.69 2.69 2.86
0.3 of the way from D to B: -1.84 -1.61 -1.61 -1.38 -1.23 -1.00 -0.82 -0.63 0.63 1.09 1.51 1.75 2.11 2.51 2.70 2.90
0.4 of the way from D to B: -1.96 -1.58 -1.54 -1.30 -1.21 -0.96 -0.78 -0.52 0.80 1.11 1.61 1.94 2.19 2.35 2.72 2.96
0.5 of the way from D to B: -1.95 -1.58 -1.48 -1.28 -1.02 -0.96 -0.77 -0.42 0.90 1.11 1.76 1.88 2.19 2.42 2.63 2.99
0.6 of the way from D to B: -1.83 -1.58 -1.44 -1.26 -0.89 -0.83 -0.78 -0.39 0.75 1.33 1.53 1.89 2.16 2.39 2.50 2.84
0.7 of the way from D to B: -1.73 -1.59 -1.41 -1.16 -0.89 -0.66 -0.64 -0.45 0.77 0.92 1.57 1.71 2.12 2.17 2.38 2.69
0.8 of the way from D to B: -1.52 -1.46 -1.37 -0.96 -0.85 -0.64 -0.57 -0.33 0.48 0.81 1.37 1.58 1.94 1.96 2.22 2.61
0.9 of the way from D to B: -1.41 -1.36 -1.08 -0.88 -0.84 -0.61 -0.45 -0.07 0.11 0.65 1.37 1.38 1.72 1.73 2.13 2.30
0.1 of the way from B to Γ: -1.42 -1.34 -1.12 -0.73 -0.67 -0.59 -0.43 -0.13 0.10 0.61 1.23 1.31 1.59 1.88 1.99 2.18
0.2 of the way from B to Γ: -1.46 -1.38 -1.12 -0.69 -0.69 -0.61 -0.54 0.00 0.03 0.63 1.28 1.34 1.57 1.88 2.00 2.18
0.3 of the way from B to Γ: -1.54 -1.37 -1.15 -0.74 -0.72 -0.64 -0.53 -0.07 0.12 0.67 1.35 1.38 1.56 1.87 2.00 2.18
0.4 of the way from B to Γ: -1.62 -1.36 -1.19 -0.86 -0.75 -0.67 -0.45 -0.19 0.23 0.73 1.39 1.43 1.57 1.86 1.99 2.18
0.5 of the way from B to Γ: -1.69 -1.37 -1.24 -0.97 -0.79 -0.71 -0.39 -0.29 0.33 0.79 1.41 1.49 1.61 1.84 1.98 2.18
0.6 of the way from B to Γ: -1.72 -1.40 -1.30 -1.06 -0.82 -0.75 -0.47 -0.25 0.41 0.85 1.42 1.55 1.67 1.82 1.95 2.17
0.7 of the way from B to Γ: -1.72 -1.46 -1.35 -1.09 -0.85 -0.79 -0.60 -0.17 0.46 0.92 1.45 1.60 1.72 1.80 1.92 2.17
0.8 of the way from B to Γ: -1.71 -1.55 -1.39 -1.08 -0.87 -0.82 -0.72 -0.11 0.49 0.97 1.49 1.65 1.75 1.77 1.87 2.17
0.9 of the way from B to Γ: -1.71 -1.62 -1.40 -1.04 -0.88 -0.84 -0.83 -0.07 0.50 1.01 1.55 1.68 1.74 1.74 1.84 2.17
0.1 of the way from Γ to A: -1.69 -1.63 -1.36 -1.03 -0.88 -0.86 -0.84 -0.06 0.49 1.01 1.57 1.67 1.74 1.75 1.83 2.15
0.2 of the way from Γ to A: -1.67 -1.56 -1.28 -1.07 -0.87 -0.82 -0.78 -0.07 0.47 0.98 1.53 1.64 1.76 1.77 1.84 2.10
0.3 of the way from Γ to A: -1.65 -1.47 -1.20 -1.07 -0.84 -0.80 -0.70 -0.09 0.45 0.93 1.49 1.59 1.77 1.80 1.87 2.03
0.4 of the way from Γ to A: -1.64 -1.40 -1.12 -1.00 -0.81 -0.77 -0.61 -0.12 0.41 0.87 1.45 1.54 1.75 1.82 1.89 1.96
0.5 of the way from Γ to A: -1.66 -1.34 -1.03 -0.89 -0.77 -0.73 -0.52 -0.18 0.36 0.81 1.41 1.50 1.70 1.84 1.87 1.96
0.6 of the way from Γ to A: -1.70 -1.32 -0.93 -0.76 -0.73 -0.69 -0.43 -0.24 0.30 0.74 1.39 1.45 1.62 1.85 1.86 1.99
0.7 of the way from Γ to A: -1.74 -1.33 -0.82 -0.69 -0.66 -0.62 -0.37 -0.27 0.24 0.68 1.37 1.41 1.55 1.82 1.88 2.02
0.8 of the way from Γ to A: -1.77 -1.37 -0.72 -0.66 -0.64 -0.51 -0.40 -0.22 0.17 0.63 1.36 1.38 1.49 1.79 1.89 2.05
0.9 of the way from Γ to A: -1.80 -1.41 -0.65 -0.63 -0.62 -0.44 -0.43 -0.15 0.10 0.59 1.36 1.36 1.47 1.76 1.90 2.06
0.1 of the way from A to E: -1.77 -1.45 -0.88 -0.85 -0.53 -0.42 -0.38 -0.17 0.14 0.73 1.32 1.38 1.63 1.71 1.89 2.18
0.2 of the way from A to E: -1.71 -1.54 -1.08 -1.03 -0.73 -0.52 -0.35 -0.08 0.31 0.81 1.44 1.50 1.76 1.85 2.05 2.21
0.3 of the way from A to E: -1.70 -1.68 -1.09 -1.05 -0.81 -0.58 -0.48 -0.12 0.65 0.73 1.67 1.73 1.78 2.04 2.21 2.30
0.4 of the way from A to E: -1.97 -1.60 -1.11 -1.01 -0.80 -0.73 -0.51 -0.30 0.81 1.04 1.49 1.76 2.02 2.15 2.39 2.42
0.5 of the way from A to E: -2.06 -1.55 -1.22 -0.96 -0.93 -0.84 -0.54 -0.33 0.99 1.07 1.55 1.71 2.05 2.07 2.47 2.51
0.6 of the way from A to E: -2.06 -1.52 -1.30 -1.17 -0.97 -0.79 -0.61 -0.29 0.84 1.14 1.64 1.79 1.83 1.95 2.44 2.58
0.7 of the way from A to E: -2.12 -1.52 -1.35 -1.32 -0.97 -0.72 -0.65 -0.28 0.68 1.11 1.46 1.68 1.79 1.97 2.52 2.56
0.8 of the way from A to E: -2.06 -1.56 -1.41 -1.35 -0.93 -0.68 -0.60 -0.33 0.54 0.91 1.30 1.55 1.91 1.92 2.49 2.70
0.9 of the way from A to E: -1.99 -1.72 -1.36 -1.30 -0.84 -0.69 -0.53 -0.41 0.46 0.67 1.27 1.44 1.89 1.97 2.51 2.80
0.1 of the way from E to Z: -1.87 -1.87 -1.32 -1.32 -0.77 -0.77 -0.49 -0.49 0.52 0.52 1.34 1.34 1.94 1.94 2.65 2.65
0.2 of the way from E to Z: -1.86 -1.86 -1.38 -1.38 -0.83 -0.83 -0.52 -0.52 0.59 0.59 1.37 1.37 1.96 1.96 2.68 2.68
0.3 of the way from E to Z: -1.84 -1.84 -1.47 -1.47 -0.93 -0.93 -0.56 -0.56 0.67 0.67 1.40 1.40 2.02 2.02 2.71 2.71
0.4 of the way from E to Z: -1.82 -1.82 -1.57 -1.57 -1.04 -1.04 -0.62 -0.62 0.76 0.76 1.43 1.43 2.09 2.09 2.73 2.73
0.5 of the way from E to Z: -1.85 -1.85 -1.66 -1.66 -1.16 -1.16 -0.69 -0.69 0.83 0.83 1.48 1.48 2.18 2.18 2.74 2.74
0.6 of the way from E to Z: -1.92 -1.92 -1.71 -1.71 -1.26 -1.26 -0.77 -0.77 0.87 0.87 1.55 1.55 2.27 2.27 2.74 2.74
0.7 of the way from E to Z: -1.88 -1.88 -1.73 -1.73 -1.33 -1.33 -0.85 -0.85 0.89 0.89 1.63 1.63 2.34 2.34 2.74 2.74
0.8 of the way from E to Z: -1.80 -1.80 -1.75 -1.75 -1.37 -1.37 -0.94 -0.94 0.89 0.89 1.71 1.71 2.38 2.38 2.76 2.76
0.9 of the way from E to Z: -1.79 -1.79 -1.73 -1.73 -1.38 -1.38 -1.00 -1.00 0.89 0.89 1.77 1.77 2.39 2.39 2.78 2.78
0.1 of the way from Z to C_2: -1.80 -1.80 -1.72 -1.72 -1.40 -1.40 -1.00 -1.00 0.90 0.90 1.79 1.79 2.38 2.38 2.79 2.79
0.2 of the way from Z to C_2: -1.80 -1.80 -1.77 -1.77 -1.40 -1.40 -0.92 -0.92 0.91 0.91 1.78 1.78 2.34 2.34 2.77 2.77
0.3 of the way from Z to C_2: -1.85 -1.85 -1.78 -1.78 -1.38 -1.38 -0.84 -0.84 0.93 0.93 1.76 1.76 2.29 2.29 2.75 2.75
0.4 of the way from Z to C_2: -1.88 -1.88 -1.77 -1.77 -1.33 -1.33 -0.75 -0.75 0.96 0.96 1.74 1.74 2.20 2.20 2.73 2.73
0.5 of the way from Z to C_2: -1.85 -1.85 -1.75 -1.75 -1.24 -1.24 -0.66 -0.66 0.99 0.99 1.72 1.72 2.09 2.09 2.73 2.73
0.6 of the way from Z to C_2: -1.83 -1.83 -1.73 -1.73 -1.13 -1.13 -0.59 -0.59 1.01 1.01 1.70 1.70 1.97 1.97 2.72 2.72
0.7 of the way from Z to C_2: -1.81 -1.81 -1.71 -1.71 -1.01 -1.01 -0.53 -0.53 1.02 1.02 1.68 1.68 1.86 1.86 2.72 2.72
0.8 of the way from Z to C_2: -1.80 -1.80 -1.70 -1.70 -0.91 -0.91 -0.48 -0.48 1.02 1.02 1.65 1.65 1.79 1.79 2.72 2.72
0.9 of the way from Z to C_2: -1.80 -1.80 -1.69 -1.69 -0.84 -0.84 -0.45 -0.45 1.02 1.02 1.61 1.61 1.76 1.76 2.72 2.72
0.1 of the way from C_2 to Y_2: -1.91 -1.72 -1.71 -1.57 -0.87 -0.78 -0.50 -0.35 0.89 1.13 1.50 1.66 1.69 1.98 2.62 2.69
0.2 of the way from C_2 to Y_2: -1.94 -1.64 -1.60 -1.50 -0.92 -0.78 -0.51 -0.32 0.83 1.03 1.59 1.73 1.76 2.19 2.45 2.56
0.3 of the way from C_2 to Y_2: -1.81 -1.51 -1.48 -1.41 -0.94 -0.82 -0.48 -0.35 0.87 0.88 1.70 1.82 1.97 2.01 2.36 2.47
0.4 of the way from C_2 to Y_2: -1.59 -1.49 -1.27 -1.25 -0.88 -0.85 -0.47 -0.40 0.74 0.98 1.69 1.72 1.87 2.12 2.36 2.43
0.5 of the way from C_2 to Y_2: -1.51 -1.41 -1.17 -0.98 -0.85 -0.64 -0.50 -0.42 0.70 0.87 1.52 1.56 1.92 2.12 2.24 2.63
0.6 of the way from C_2 to Y_2: -1.56 -1.39 -1.10 -0.93 -0.57 -0.52 -0.45 -0.39 0.52 0.73 1.26 1.64 1.86 2.06 2.09 2.50
0.7 of the way from C_2 to Y_2: -1.56 -1.48 -1.05 -0.81 -0.66 -0.54 -0.39 -0.21 0.35 0.63 1.30 1.60 1.71 1.78 2.09 2.42
0.8 of the way from C_2 to Y_2: -1.62 -1.57 -1.00 -0.83 -0.76 -0.72 -0.40 -0.22 0.46 0.53 1.46 1.50 1.63 1.70 2.00 2.37
0.9 of the way from C_2 to Y_2: -1.79 -1.60 -1.02 -0.99 -0.89 -0.82 -0.34 -0.24 0.25 0.78 1.53 1.61 1.66 1.75 1.88 2.15
0.1 of the way from Y_2 to Γ: -1.89 -1.58 -1.14 -0.98 -0.89 -0.78 -0.44 -0.23 0.18 0.96 1.60 1.65 1.68 1.75 1.79 1.92
0.2 of the way from Y_2 to Γ: -1.87 -1.57 -1.23 -0.96 -0.89 -0.78 -0.40 -0.31 0.25 0.97 1.62 1.66 1.68 1.75 1.78 1.91
0.3 of the way from Y_2 to Γ: -1.84 -1.56 -1.29 -0.98 -0.89 -0.79 -0.42 -0.34 0.33 0.98 1.64 1.66 1.66 1.77 1.78 1.90
0.4 of the way from Y_2 to Γ: -1.81 -1.56 -1.30 -1.02 -0.89 -0.80 -0.52 -0.28 0.41 0.98 1.63 1.66 1.69 1.77 1.79 1.89
0.5 of the way from Y_2 to Γ: -1.78 -1.58 -1.29 -1.08 -0.89 -0.81 -0.61 -0.22 0.46 0.99 1.60 1.67 1.73 1.77 1.82 1.89
0.6 of the way from Y_2 to Γ: -1.75 -1.60 -1.29 -1.10 -0.89 -0.82 -0.70 -0.17 0.50 1.00 1.59 1.67 1.74 1.76 1.84 1.94
0.7 of the way from Y_2 to Γ: -1.73 -1.62 -1.33 -1.07 -0.89 -0.83 -0.78 -0.12 0.51 1.01 1.58 1.68 1.74 1.75 1.84 2.02
0.8 of the way from Y_2 to Γ: -1.71 -1.64 -1.37 -1.03 -0.89 -0.84 -0.84 -0.09 0.51 1.02 1.58 1.69 1.74 1.74 1.84 2.09
0.9 of the way from Y_2 to Γ: -1.70 -1.65 -1.39 -1.00 -0.89 -0.89 -0.84 -0.06 0.51 1.02 1.58 1.69 1.73 1.73 1.83 2.15
The bands nearest the Fermi level, in eV from it, for the down spin:
Γ: -1.84 -1.57 -1.55 -1.13 -1.12 -1.01 -0.98 -0.65 0.33 0.89 1.43 1.44 1.56 1.71 1.84 2.04
Z: -2.35 -2.35 -2.19 -2.19 -1.80 -1.80 -1.53 -1.53 0.90 0.90 1.67 1.67 1.91 1.91 2.53 2.53
D: -2.25 -2.25 -1.74 -1.74 -1.52 -1.52 -1.41 -1.41 0.57 0.57 1.19 1.19 2.01 2.01 2.40 2.40
B: -1.61 -1.53 -1.24 -0.96 -0.89 -0.75 -0.56 -0.38 0.09 0.53 1.13 1.22 1.52 1.62 2.06 2.07
A: -2.09 -1.84 -0.96 -0.93 -0.76 -0.58 -0.51 -0.16 -0.10 0.64 1.15 1.16 1.35 1.48 1.57 2.05
E: -2.28 -2.28 -1.88 -1.88 -1.29 -1.29 -0.80 -0.80 0.49 0.49 1.09 1.09 1.79 1.79 1.99 1.99
C_2: -2.44 -2.44 -2.10 -2.10 -1.65 -1.65 -0.82 -0.82 0.80 0.80 1.52 1.52 1.74 1.74 2.29 2.29
Y_2: -2.04 -1.70 -1.35 -1.14 -1.11 -0.94 -0.91 -0.49 0.06 0.78 1.46 1.51 1.54 1.68 1.69 1.92
0.1 of the way from Γ to Z: -1.79 -1.47 -1.40 -1.28 -1.14 -0.97 -0.91 -0.55 0.35 0.70 1.35 1.42 1.58 1.76 2.04 2.08
0.2 of the way from Γ to Z: -1.73 -1.43 -1.41 -1.21 -0.97 -0.93 -0.72 -0.50 0.37 0.46 1.27 1.48 1.53 1.81 2.08 2.35
0.3 of the way from Γ to Z: -1.69 -1.52 -1.41 -1.28 -0.99 -0.84 -0.59 -0.54 0.38 0.52 1.27 1.38 1.77 1.79 2.13 2.38
0.4 of the way from Γ to Z: -1.76 -1.68 -1.40 -1.38 -1.12 -1.06 -0.68 -0.58 0.49 0.81 1.12 1.61 1.72 2.02 2.20 2.37
0.5 of the way from Γ to Z: -1.96 -1.74 -1.48 -1.47 -1.34 -1.31 -0.89 -0.74 0.76 0.77 1.34 1.51 1.94 2.11 2.31 2.38
0.6 of the way from Γ to Z: -2.00 -1.92 -1.72 -1.62 -1.47 -1.46 -1.08 -0.99 0.74 0.93 1.47 1.51 2.08 2.09 2.42 2.42
0.7 of the way from Γ to Z: -2.16 -2.12 -1.90 -1.78 -1.55 -1.48 -1.29 -1.28 0.82 0.90 1.51 1.61 2.03 2.12 2.46 2.47
0.8 of the way from Γ to Z: -2.34 -2.22 -2.16 -1.75 -1.64 -1.58 -1.51 -1.47 0.84 0.94 1.44 1.75 1.99 2.04 2.49 2.49
0.9 of the way from Γ to Z: -2.38 -2.33 -2.23 -1.95 -1.78 -1.70 -1.57 -1.50 0.84 0.98 1.48 1.82 1.91 1.95 2.52 2.52
0.1 of the way from Z to D: -2.35 -2.35 -2.16 -2.16 -1.79 -1.79 -1.53 -1.53 0.89 0.89 1.65 1.65 1.93 1.93 2.52 2.52
0.2 of the way from Z to D: -2.36 -2.36 -2.07 -2.07 -1.77 -1.77 -1.53 -1.53 0.86 0.86 1.60 1.60 1.97 1.97 2.50 2.50
0.3 of the way from Z to D: -2.36 -2.36 -1.98 -1.98 -1.73 -1.73 -1.53 -1.53 0.81 0.81 1.52 1.52 2.02 2.02 2.47 2.47
0.4 of the way from Z to D: -2.36 -2.36 -1.91 -1.91 -1.67 -1.67 -1.53 -1.53 0.76 0.76 1.44 1.44 2.06 2.06 2.44 2.44
0.5 of the way from Z to D: -2.36 -2.36 -1.85 -1.85 -1.60 -1.60 -1.52 -1.52 0.72 0.72 1.35 1.35 2.08 2.08 2.42 2.42
0.6 of the way from Z to D: -2.34 -2.34 -1.81 -1.81 -1.56 -1.56 -1.50 -1.50 0.68 0.68 1.27 1.27 2.09 2.09 2.41 2.41
0.7 of the way from Z to D: -2.31 -2.31 -1.78 -1.78 -1.54 -1.54 -1.46 -1.46 0.64 0.64 1.22 1.22 2.07 2.07 2.40 2.40
0.8 of the way from Z to D: -2.28 -2.28 -1.76 -1.76 -1.53 -1.53 -1.43 -1.43 0.61 0.61 1.20 1.20 2.04 2.04 2.40 2.40
0.9 of the way from Z to D: -2.26 -2.26 -1.74 -1.74 -1.52 -1.52 -1.42 -1.42 0.58 0.58 1.19 1.19 2.02 2.02 2.40 2.40
0.1 of the way from D to B: -2.25 -2.24 -1.74 -1.68 -1.54 -1.50 -1.47 -1.35 0.58 0.63 1.15 1.31 1.97 2.04 2.37 2.46
0.2 of the way from D to B: -2.24 -2.12 -1.77 -1.63 -1.61 -1.45 -1.34 -1.32 0.59 0.78 1.24 1.40 1.95 2.06 2.37 2.54
0.3 of the way from D to B: -2.14 -2.07 -1.79 -1.68 -1.61 -1.35 -1.27 -1.20 0.64 0.97 1.41 1.42 1.98 2.04 2.43 2.56
0.4 of the way from D to B: -2.16 -1.94 -1.80 -1.71 -1.52 -1.30 -1.14 -1.09 0.79 0.99 1.49 1.60 1.98 2.00 2.48 2.54
0.5 of the way from D to B: -2.17 -1.93 -1.71 -1.60 -1.42 -1.26 -1.00 -1.00 0.83 1.02 1.66 1.69 1.89 1.97 2.38 2.56
0.6 of the way from D to B: -2.06 -1.97 -1.54 -1.51 -1.25 -1.20 -0.92 -0.90 0.68 1.17 1.54 1.68 1.93 1.93 2.27 2.47
0.7 of the way from D to B: -1.89 -1.88 -1.51 -1.40 -1.13 -1.00 -0.88 -0.80 0.65 0.83 1.46 1.60 1.89 1.94 2.18 2.38
0.8 of the way from D to B: -1.67 -1.62 -1.50 -1.27 -1.00 -0.92 -0.87 -0.47 0.36 0.66 1.27 1.52 1.77 1.84 2.11 2.33
0.9 of the way from D to B: -1.60 -1.54 -1.18 -1.14 -1.02 -0.86 -0.61 -0.29 0.07 0.55 1.22 1.31 1.61 1.66 2.07 2.16
0.1 of the way from B to Γ: -1.63 -1.51 -1.25 -0.97 -0.90 -0.76 -0.62 -0.32 0.06 0.53 1.15 1.23 1.52 1.62 2.06 2.07
0.2 of the way from B to Γ: -1.67 -1.46 -1.28 -0.98 -0.93 -0.77 -0.71 -0.22 0.00 0.55 1.21 1.24 1.52 1.62 2.06 2.06
0.3 of the way from B to Γ: -1.69 -1.42 -1.32 -1.01 -0.97 -0.79 -0.79 -0.17 -0.03 0.58 1.27 1.28 1.52 1.61 2.05 2.05
0.4 of the way from B to Γ: -1.71 -1.40 -1.37 -1.03 -1.00 -0.87 -0.83 -0.25 0.05 0.63 1.29 1.34 1.53 1.60 2.03 2.05
0.5 of the way from B to Γ: -1.71 -1.41 -1.41 -1.06 -1.02 -0.94 -0.87 -0.35 0.14 0.68 1.32 1.39 1.57 1.58 2.00 2.05
0.6 of the way from B to Γ: -1.72 -1.46 -1.43 -1.08 -1.04 -1.00 -0.91 -0.45 0.21 0.74 1.34 1.42 1.56 1.62 1.97 2.04
0.7 of the way from B to Γ: -1.73 -1.52 -1.45 -1.10 -1.09 -0.99 -0.95 -0.53 0.27 0.80 1.36 1.46 1.53 1.66 1.93 2.04
0.8 of the way from B to Γ: -1.75 -1.57 -1.48 -1.13 -1.11 -0.98 -0.98 -0.59 0.30 0.84 1.39 1.50 1.50 1.69 1.89 2.04
0.9 of the way from B to Γ: -1.80 -1.59 -1.52 -1.14 -1.12 -1.00 -0.98 -0.64 0.32 0.88 1.41 1.47 1.54 1.71 1.86 2.04
0.1 of the way from Γ to A: -1.79 -1.57 -1.52 -1.14 -1.12 -1.00 -0.98 -0.64 0.32 0.89 1.40 1.47 1.55 1.71 1.85 2.02
0.2 of the way from Γ to A: -1.71 -1.54 -1.46 -1.14 -1.10 -0.99 -0.99 -0.61 0.31 0.87 1.36 1.49 1.51 1.70 1.86 1.99
0.3 of the way from Γ to A: -1.64 -1.52 -1.39 -1.12 -1.08 -0.98 -0.96 -0.56 0.28 0.85 1.31 1.45 1.51 1.67 1.84 1.96
0.4 of the way from Γ to A: -1.63 -1.52 -1.30 -1.05 -1.05 -0.95 -0.93 -0.51 0.25 0.82 1.28 1.38 1.51 1.64 1.78 1.97
0.5 of the way from Γ to A: -1.68 -1.55 -1.20 -1.02 -0.95 -0.90 -0.89 -0.45 0.22 0.78 1.24 1.32 1.51 1.59 1.70 2.00
0.6 of the way from Γ to A: -1.77 -1.60 -1.11 -0.99 -0.86 -0.86 -0.81 -0.40 0.17 0.74 1.21 1.26 1.50 1.53 1.63 2.02
0.7 of the way from Γ to A: -1.88 -1.67 -1.04 -0.97 -0.82 -0.77 -0.69 -0.34 0.11 0.70 1.19 1.21 1.46 1.50 1.59 2.04
0.8 of the way from Γ to A: -1.99 -1.75 -0.99 -0.95 -0.79 -0.68 -0.59 -0.28 0.04 0.67 1.17 1.18 1.41 1.49 1.57 2.05
0.9 of the way from Γ to A: -2.06 -1.81 -0.97 -0.94 -0.77 -0.61 -0.53 -0.22 -0.04 0.65 1.16 1.17 1.37 1.48 1.57 2.06
0.1 of the way from A to E: -2.08 -1.77 -1.08 -1.03 -0.89 -0.55 -0.48 -0.36 0.02 0.72 1.18 1.20 1.45 1.51 1.65 2.05
0.2 of the way from A to E: -2.06 -1.65 -1.41 -1.39 -0.83 -0.71 -0.51 -0.49 0.25 0.67 1.38 1.41 1.54 1.59 1.89 2.04
0.3 of the way from A to E: -2.05 -1.76 -1.64 -1.61 -0.95 -0.89 -0.64 -0.49 0.57 0.61 1.50 1.55 1.73 1.81 2.06 2.06
0.4 of the way from A to E: -2.06 -2.03 -1.71 -1.65 -1.18 -1.00 -0.77 -0.55 0.64 0.94 1.43 1.55 1.95 1.99 2.04 2.15
0.5 of the way from A to E: -2.26 -2.01 -1.73 -1.70 -1.36 -1.20 -0.88 -0.59 0.84 0.94 1.53 1.53 1.88 1.94 2.11 2.14
0.6 of the way from A to E: -2.39 -2.03 -1.74 -1.71 -1.47 -1.39 -0.94 -0.61 0.75 1.02 1.49 1.63 1.67 1.89 2.02 2.12
0.7 of the way from A to E: -2.35 -2.16 -1.75 -1.65 -1.55 -1.45 -0.95 -0.63 0.59 1.01 1.44 1.48 1.53 1.88 2.01 2.05
0.8 of the way from A to E: -2.29 -2.29 -1.79 -1.75 -1.44 -1.42 -0.92 -0.67 0.49 0.82 1.26 1.28 1.65 1.86 2.00 2.01
0.9 of the way from A to E: -2.31 -2.27 -1.90 -1.79 -1.36 -1.30 -0.87 -0.72 0.46 0.62 1.14 1.14 1.74 1.83 1.99 2.01
0.1 of the way from E to Z: -2.26 -2.26 -1.88 -1.88 -1.31 -1.31 -0.82 -0.82 0.51 0.51 1.11 1.11 1.80 1.80 2.00 2.00
0.2 of the way from E to Z: -2.24 -2.24 -1.88 -1.88 -1.36 -1.36 -0.89 -0.89 0.55 0.55 1.16 1.16 1.83 1.83 2.01 2.01
0.3 of the way from E to Z: -2.21 -2.21 -1.88 -1.88 -1.45 -1.45 -1.00 -1.00 0.60 0.60 1.24 1.24 1.86 1.86 2.04 2.04
0.4 of the way from E to Z: -2.21 -2.21 -1.89 -1.89 -1.54 -1.54 -1.13 -1.13 0.67 0.67 1.33 1.33 1.89 1.89 2.09 2.09
0.5 of the way from E to Z: -2.21 -2.21 -1.91 -1.91 -1.61 -1.61 -1.26 -1.26 0.73 0.73 1.42 1.42 1.90 1.90 2.17 2.17
0.6 of the way from E to Z: -2.24 -2.24 -1.97 -1.97 -1.66 -1.66 -1.39 -1.39 0.79 0.79 1.50 1.50 1.91 1.91 2.25 2.25
0.7 of the way from E to Z: -2.27 -2.27 -2.05 -2.05 -1.68 -1.68 -1.48 -1.48 0.84 0.84 1.57 1.57 1.91 1.91 2.35 2.35
0.8 of the way from E to Z: -2.31 -2.31 -2.12 -2.12 -1.73 -1.73 -1.52 -1.52 0.87 0.87 1.62 1.62 1.92 1.92 2.43 2.43
0.9 of the way from E to Z: -2.34 -2.34 -2.17 -2.17 -1.78 -1.78 -1.53 -1.53 0.89 0.89 1.66 1.66 1.91 1.91 2.50 2.50
0.1 of the way from Z to C_2: -2.34 -2.34 -2.19 -2.19 -1.79 -1.79 -1.53 -1.53 0.90 0.90 1.66 1.66 1.92 1.92 2.52 2.52
0.2 of the way from Z to C_2: -2.31 -2.31 -2.17 -2.17 -1.75 -1.75 -1.53 -1.53 0.90 0.90 1.65 1.65 1.95 1.95 2.48 2.48
0.3 of the way from Z to C_2: -2.30 -2.30 -2.16 -2.16 -1.69 -1.69 -1.51 -1.51 0.89 0.89 1.64 1.64 1.98 1.98 2.40 2.40
0.4 of the way from Z to C_2: -2.30 -2.30 -2.14 -2.14 -1.66 -1.66 -1.44 -1.44 0.88 0.88 1.62 1.62 2.00 2.00 2.32 2.32
0.5 of the way from Z to C_2: -2.31 -2.31 -2.13 -2.13 -1.64 -1.64 -1.32 -1.32 0.86 0.86 1.61 1.61 2.01 2.01 2.24 2.24
0.6 of the way from Z to C_2: -2.34 -2.34 -2.12 -2.12 -1.64 -1.64 -1.19 -1.19 0.85 0.85 1.60 1.60 1.95 1.95 2.22 2.22
0.7 of the way from Z to C_2: -2.38 -2.38 -2.11 -2.11 -1.65 -1.65 -1.05 -1.05 0.83 0.83 1.58 1.58 1.87 1.87 2.23 2.23
0.8 of the way from Z to C_2: -2.41 -2.41 -2.10 -2.10 -1.65 -1.65 -0.93 -0.93 0.81 0.81 1.56 1.56 1.79 1.79 2.26 2.26
0.9 of the way from Z to C_2: -2.44 -2.44 -2.10 -2.10 -1.65 -1.65 -0.85 -0.85 0.80 0.80 1.53 1.53 1.75 1.75 2.29 2.29
0.1 of the way from C_2 to Y_2: -2.47 -2.28 -2.19 -1.96 -1.72 -1.60 -0.82 -0.81 0.73 0.89 1.44 1.58 1.66 1.81 2.25 2.36
0.2 of the way from C_2 to Y_2: -2.47 -2.08 -2.05 -1.84 -1.77 -1.55 -0.82 -0.79 0.74 0.94 1.40 1.61 1.61 1.85 2.24 2.38
0.3 of the way from C_2 to Y_2: -2.39 -1.89 -1.78 -1.75 -1.72 -1.47 -0.82 -0.77 0.82 0.86 1.49 1.57 1.63 1.83 2.23 2.25
0.4 of the way from C_2 to Y_2: -2.19 -1.85 -1.65 -1.52 -1.44 -1.30 -0.80 -0.74 0.77 0.89 1.47 1.57 1.62 1.78 2.04 2.26
0.5 of the way from C_2 to Y_2: -2.03 -1.80 -1.59 -1.29 -1.12 -1.04 -0.75 -0.72 0.74 0.79 1.29 1.47 1.70 1.81 1.86 2.24
0.6 of the way from C_2 to Y_2: -1.95 -1.69 -1.49 -1.11 -1.00 -0.73 -0.65 -0.64 0.48 0.74 1.12 1.47 1.63 1.71 1.88 2.19
0.7 of the way from C_2 to Y_2: -1.92 -1.65 -1.26 -1.03 -0.94 -0.69 -0.62 -0.56 0.34 0.56 1.22 1.34 1.52 1.63 1.90 2.11
0.8 of the way from C_2 to Y_2: -1.94 -1.62 -1.15 -1.00 -0.96 -0.82 -0.81 -0.58 0.37 0.52 1.20 1.37 1.52 1.59 1.84 2.05
0.9 of the way from C_2 to Y_2: -2.00 -1.61 -1.28 -1.22 -0.97 -0.96 -0.91 -0.49 0.17 0.69 1.33 1.45 1.50 1.67 1.73 2.05
0.1 of the way from Y_2 to Γ: -2.01 -1.69 -1.35 -1.14 -1.13 -0.94 -0.92 -0.48 0.07 0.78 1.46 1.50 1.54 1.66 1.72 1.92
0.2 of the way from Y_2 to Γ: -1.94 -1.69 -1.35 -1.18 -1.14 -0.94 -0.94 -0.47 0.09 0.79 1.45 1.50 1.53 1.65 1.74 1.91
0.3 of the way from Y_2 to Γ: -1.87 -1.69 -1.34 -1.24 -1.14 -0.96 -0.95 -0.47 0.13 0.80 1.45 1.49 1.52 1.65 1.75 1.90
0.4 of the way from Y_2 to Γ: -1.82 -1.71 -1.32 -1.27 -1.14 -0.99 -0.96 -0.49 0.18 0.81 1.48 1.48 1.51 1.67 1.76 1.89
0.5 of the way from Y_2 to Γ: -1.77 -1.74 -1.36 -1.22 -1.13 -1.02 -0.97 -0.53 0.22 0.83 1.47 1.50 1.51 1.70 1.77 1.88
0.6 of the way from Y_2 to Γ: -1.78 -1.72 -1.40 -1.16 -1.13 -1.04 -0.98 -0.57 0.26 0.85 1.46 1.48 1.53 1.72 1.81 1.88
0.7 of the way from Y_2 to Γ: -1.80 -1.68 -1.44 -1.13 -1.12 -1.05 -0.99 -0.60 0.29 0.86 1.45 1.47 1.55 1.72 1.83 1.92
0.8 of the way from Y_2 to Γ: -1.82 -1.64 -1.48 -1.12 -1.12 -1.02 -1.00 -0.63 0.31 0.88 1.44 1.45 1.56 1.72 1.84 1.98
0.9 of the way from Y_2 to Γ: -1.83 -1.60 -1.52 -1.13 -1.12 -1.00 -0.99 -0.65 0.32 0.89 1.43 1.45 1.56 1.71 1.84 2.02
The density of states per eV and atom, smeared by 0.1 eV, against the energy in eV from the Fermi level. An orbital's share counts only what lies in the atoms' spheres. Energies with no states are left out. Columns: total, F p, Mn d, As p, Te p, Te d, up, down.
-8.0: 0.20 0.12 0.02 0.00 0.00 0.00 0.20 0.00
-7.8: 0.15 0.10 0.01 0.00 0.00 0.00 0.15 0.00
-7.6: 0.11 0.07 0.00 0.00 0.00 0.00 0.04 0.07
-7.4: 0.44 0.29 0.03 0.00 0.00 0.00 0.20 0.24
-7.2: 0.18 0.12 0.01 0.00 0.00 0.00 0.08 0.10
-7.0: 0.09 0.06 0.00 0.00 0.00 0.00 0.00 0.09
-6.8: 0.20 0.13 0.01 0.00 0.00 0.00 0.03 0.17
-6.6: 0.33 0.20 0.03 0.00 0.01 0.00 0.29 0.04
-6.4: 0.45 0.27 0.04 0.00 0.01 0.00 0.44 0.01
-6.2: 0.48 0.28 0.03 0.01 0.02 0.00 0.29 0.19
-6.0: 0.52 0.30 0.02 0.01 0.03 0.00 0.14 0.37
-5.8: 0.56 0.33 0.02 0.02 0.03 0.00 0.15 0.41
-5.6: 0.46 0.24 0.01 0.03 0.04 0.00 0.20 0.26
-5.4: 0.44 0.17 0.01 0.04 0.06 0.00 0.15 0.30
-5.2: 0.56 0.09 0.01 0.07 0.13 0.00 0.29 0.28
-5.0: 0.55 0.05 0.01 0.06 0.15 0.00 0.27 0.28
-4.8: 0.65 0.03 0.02 0.06 0.20 0.00 0.37 0.27
-4.6: 0.67 0.03 0.02 0.08 0.20 0.00 0.30 0.37
-4.4: 0.56 0.02 0.04 0.06 0.16 0.00 0.31 0.25
-4.2: 0.58 0.01 0.05 0.06 0.17 0.00 0.35 0.23
-4.0: 0.75 0.01 0.09 0.07 0.22 0.00 0.42 0.34
-3.8: 0.76 0.01 0.13 0.05 0.22 0.00 0.48 0.28
-3.6: 0.73 0.01 0.17 0.05 0.19 0.00 0.47 0.26
-3.4: 0.93 0.02 0.38 0.04 0.17 0.00 0.67 0.26
-3.2: 1.01 0.02 0.45 0.05 0.17 0.00 0.73 0.28
-3.0: 1.08 0.03 0.47 0.04 0.19 0.00 0.77 0.30
-2.8: 0.91 0.03 0.33 0.04 0.19 0.00 0.60 0.31
-2.6: 0.74 0.02 0.19 0.04 0.19 0.00 0.49 0.25
-2.4: 0.56 0.02 0.10 0.03 0.16 0.00 0.34 0.21
-2.2: 0.61 0.01 0.07 0.03 0.20 0.00 0.34 0.27
-2.0: 0.62 0.02 0.08 0.03 0.20 0.00 0.34 0.27
-1.8: 0.67 0.02 0.09 0.02 0.22 0.01 0.35 0.33
-1.6: 0.88 0.03 0.09 0.03 0.31 0.01 0.43 0.46
-1.4: 0.74 0.02 0.07 0.03 0.27 0.01 0.39 0.36
-1.2: 0.61 0.01 0.04 0.03 0.24 0.01 0.29 0.33
-1.0: 0.64 0.01 0.04 0.03 0.25 0.01 0.32 0.32
-0.8: 0.62 0.01 0.04 0.03 0.25 0.01 0.36 0.26
-0.6: 0.54 0.01 0.05 0.02 0.21 0.01 0.34 0.20
-0.4: 0.32 0.01 0.03 0.01 0.12 0.00 0.25 0.07
-0.2: 0.15 0.00 0.02 0.01 0.06 0.00 0.14 0.01
0.0: 0.06 0.00 0.00 0.00 0.02 0.00 0.04 0.02
0.2: 0.05 0.00 0.00 0.00 0.02 0.00 0.02 0.03
0.4: 0.19 0.00 0.00 0.03 0.06 0.00 0.09 0.11
0.6: 0.37 0.00 0.01 0.05 0.11 0.01 0.16 0.21
0.8: 0.44 0.00 0.01 0.06 0.14 0.01 0.21 0.23
1.0: 0.31 0.00 0.01 0.04 0.10 0.01 0.18 0.13
1.2: 0.24 0.00 0.01 0.02 0.08 0.01 0.08 0.15
1.4: 0.59 0.00 0.04 0.04 0.22 0.01 0.23 0.36
1.6: 0.70 0.00 0.05 0.05 0.25 0.02 0.35 0.35
1.8: 0.71 0.00 0.07 0.07 0.23 0.02 0.34 0.38
2.0: 0.68 0.00 0.09 0.08 0.20 0.02 0.30 0.38
2.2: 0.55 0.00 0.09 0.07 0.15 0.01 0.26 0.29
2.4: 0.79 0.01 0.32 0.06 0.13 0.01 0.20 0.60
2.6: 1.04 0.01 0.45 0.08 0.16 0.02 0.26 0.78
2.8: 0.99 0.01 0.42 0.11 0.14 0.02 0.27 0.73
3.0: 0.79 0.00 0.33 0.08 0.12 0.02 0.18 0.61
3.2: 0.76 0.01 0.30 0.08 0.13 0.02 0.15 0.61
3.4: 0.63 0.01 0.23 0.07 0.11 0.01 0.15 0.48
3.6: 0.48 0.01 0.19 0.05 0.07 0.01 0.13 0.35
3.8: 0.30 0.01 0.10 0.03 0.05 0.01 0.05 0.25
4.0: 0.17 0.00 0.03 0.02 0.03 0.01 0.06 0.11
4.2: 0.07 0.00 0.00 0.00 0.01 0.00 0.06 0.01
4.4: 0.19 0.00 0.00 0.01 0.02 0.02 0.18 0.01
4.6: 0.36 0.01 0.01 0.01 0.04 0.03 0.31 0.06
4.8: 0.46 0.00 0.01 0.02 0.05 0.04 0.27 0.19
5.0: 0.54 0.00 0.02 0.03 0.05 0.06 0.25 0.29
5.2: 0.49 0.01 0.02 0.03 0.04 0.05 0.24 0.25
5.4: 0.45 0.00 0.01 0.01 0.04 0.05 0.21 0.23
5.6: 0.51 0.01 0.01 0.01 0.04 0.05 0.28 0.23
5.8: 0.61 0.01 0.01 0.01 0.05 0.07 0.29 0.33
6.0: 0.57 0.01 0.01 0.01 0.04 0.06 0.23 0.33
6.2: 0.55 0.01 0.01 0.01 0.04 0.07 0.25 0.31
6.4: 0.51 0.01 0.01 0.01 0.04 0.06 0.27 0.23
6.6: 0.54 0.01 0.01 0.01 0.04 0.07 0.25 0.28
6.8: 0.61 0.01 0.01 0.01 0.04 0.08 0.30 0.31
7.0: 0.60 0.01 0.01 0.01 0.04 0.09 0.30 0.31
7.2: 0.55 0.01 0.01 0.01 0.04 0.08 0.25 0.30
7.4: 0.57 0.01 0.01 0.01 0.04 0.08 0.32 0.25
7.6: 0.65 0.01 0.01 0.01 0.04 0.10 0.36 0.29
7.8: 0.63 0.01 0.01 0.01 0.04 0.10 0.31 0.32

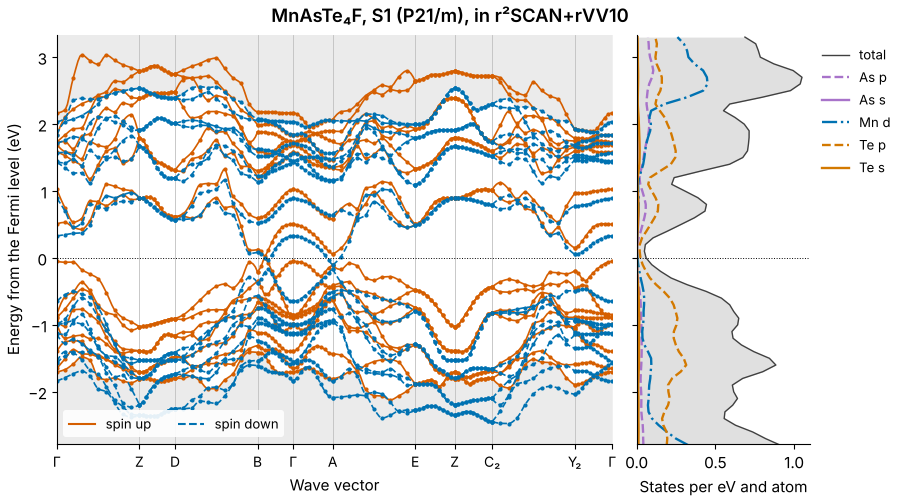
Bands and density of states of S1, in its cell of 14 atoms. It is a metal. Dots are calculated levels and lines join them in order of energy; only 16 bands round the Fermi level were kept for each spin, and any others lie in the grey areas.

S10, an ordered state, has 14 atoms in the cell that was calculated.
Its relaxation, from the learned potential's structure, with the volume in Å³/atom, the pressure in GPa, the largest force in eV/Å and the energy in meV/atom above the last step's:
25.980 +0.88 0.236 +2.14
26.502 +0.23 0.226 +0.86
26.394 +0.18 0.059 -1.01
26.483 -0.08 0.055 -1.01
26.443 +0.02 0.009 -1.27
26.443 +0.09 0.092 +0.67
25.915 +0.51 0.089 +1.51
26.506 -0.11 0.025 +0.08
26.378 +0.07 0.013 +0.01
26.412 +0.04 0.004 0.00
Relaxed:
P21; a 9.865, b 4.145, c 9.975, α 90.0, β 115.0, γ 90.0
Mn 2a 0.450 0.674 0.352
Te 2a 0.623 0.785 0.920
Te 2a 0.849 0.209 0.650
Te 2a 0.745 0.763 0.370
Te 2a 0.007 0.219 0.126
As 2a 0.671 0.212 0.148
F 2a 0.459 0.174 0.415
Mn has 6 Te/F at 2.11–2.97 Å; As has 5 Te at 2.70–3.18 Å; Te–Te contacts of 2.91–3.14 Å.
By those neighbours, the Mn polyhedra share corners and edges with one another and form chains; the As polyhedra share edges with one another and form chains. All the bonds between cations and anions together form isolated groups and sheets.

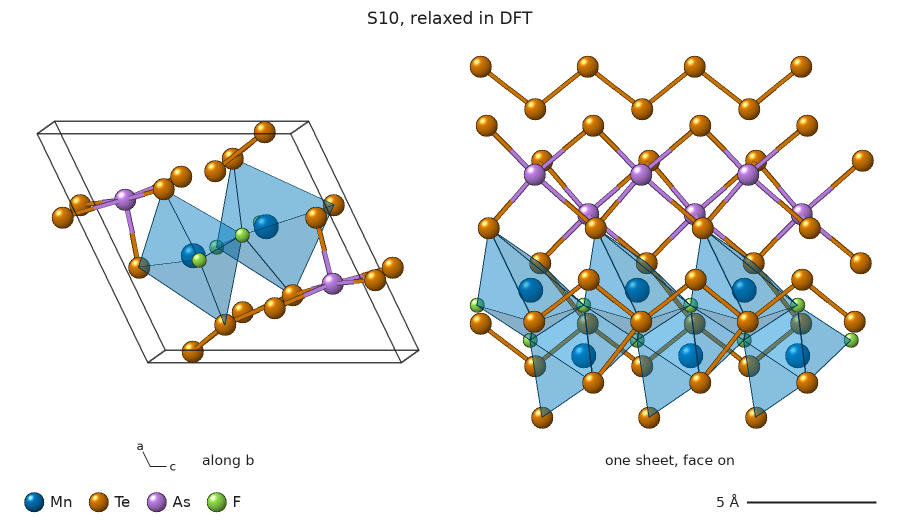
S10, relaxed in DFT, seen along b (left) and as one sheet, face on (right), with its conventional cell outlined. Polyhedra are drawn round Mn.

Volume 26.41 Å³/atom. Energy +15.7 meV/atom above DFT's lowest, where the learned potential had +15.9 above its own lowest of these.
On the final k-mesh, 6×3×3, the largest force is 0.004 eV/Å.
The gap is 0.06 eV, and the smallest direct one 0.24 eV.
The valence top lies at 0.5 of the way from A to E in the up spin, and is, by the weights at the k-mesh's own edge, 64% Te p, 17% Mn d, 6% As p, 4% F p and 3% As s. Its inverse masses along x, y and z are 4.41, 2.07 and 4.82 per electron mass.
The conduction bottom lies at A in the down spin, and is, by the weights at the k-mesh's own edge, 68% Te p, 16% As p, 6% Te s, 4% Te d and 3% Mn d. Its inverse masses along x, y and z are 1.10, 10.21 and 2.68 per electron mass.
The net moment's size is 10.00 μB for the 14 atoms, with F 0.10 and Mn 4.35 in the atoms' spheres.
The relaxation and the bands in r²SCAN+rVV10 took 4350 s on 16 CPU cores (Intel(R) Xeon(R) Processor).
The bands nearest the valence top, in eV from it, for the up spin:
Γ: -2.10 -1.95 -1.62 -1.13 -0.85 -0.85 -0.39 -0.35 0.55 0.63 1.07 1.37 1.84 1.84 2.04 2.11
Z: -1.79 -1.79 -1.75 -1.75 -1.30 -1.30 -0.94 -0.94 0.80 0.80 1.61 1.61 2.23 2.23 2.78 2.78
D: -1.83 -1.83 -1.67 -1.67 -1.32 -1.32 -0.98 -0.98 0.73 0.73 1.48 1.48 2.35 2.35 2.64 2.64
B: -1.87 -1.55 -1.04 -0.98 -0.94 -0.79 -0.47 -0.45 0.32 0.71 0.95 1.02 1.79 1.96 2.13 2.25
A: -1.61 -1.41 -1.20 -1.14 -0.91 -0.56 -0.55 -0.04 0.20 0.45 1.27 1.37 1.47 1.66 1.80 1.95
E: -1.87 -1.87 -1.34 -1.34 -0.94 -0.94 -0.34 -0.34 0.36 0.36 1.30 1.30 2.02 2.02 2.78 2.78
C_2: -1.65 -1.65 -1.48 -1.48 -0.85 -0.85 -0.47 -0.47 0.42 0.42 1.28 1.28 1.91 1.91 3.03 3.04
Y_2: -1.89 -1.83 -1.51 -1.47 -0.95 -0.62 -0.42 -0.33 0.35 0.39 1.32 1.33 1.51 1.67 2.11 2.19
0.25 of the way from Γ to Z: -1.79 -1.79 -1.66 -1.05 -0.94 -0.77 -0.49 -0.20 0.47 0.57 1.23 1.44 1.83 2.01 2.32 2.43
0.5 of the way from Γ to Z: -1.70 -1.69 -1.51 -1.15 -0.94 -0.88 -0.66 -0.48 0.51 0.56 1.61 1.64 1.94 2.48 2.65 2.75
0.75 of the way from Γ to Z: -1.73 -1.69 -1.61 -1.61 -1.22 -1.11 -0.82 -0.72 0.59 0.61 1.45 1.85 2.17 2.49 2.77 2.92
0.25 of the way from Z to D: -1.79 -1.79 -1.66 -1.66 -1.30 -1.30 -0.92 -0.92 0.65 0.65 1.60 1.60 2.27 2.27 2.86 2.86
0.5 of the way from Z to D: -1.84 -1.84 -1.62 -1.62 -1.26 -1.26 -0.79 -0.79 0.37 0.37 1.64 1.64 2.33 2.33 2.86 2.86
0.75 of the way from Z to D: -1.88 -1.88 -1.66 -1.66 -1.27 -1.27 -0.85 -0.85 0.48 0.48 1.60 1.60 2.37 2.37 2.69 2.69
0.25 of the way from D to B: -2.08 -1.73 -1.56 -1.48 -1.30 -1.02 -1.00 -0.49 0.43 0.53 1.43 1.81 2.19 2.54 2.62 2.92
0.5 of the way from D to B: -2.09 -1.73 -1.29 -1.21 -1.02 -0.92 -0.71 -0.59 0.52 0.74 1.34 1.89 2.09 2.58 2.63 2.86
0.75 of the way from D to B: -1.79 -1.74 -1.36 -1.36 -1.02 -0.67 -0.67 -0.36 0.53 0.69 1.52 1.56 1.89 2.08 2.23 2.43
0.25 of the way from B to Γ: -1.93 -1.52 -1.21 -1.08 -0.80 -0.76 -0.61 -0.22 0.24 0.53 1.04 1.31 1.70 1.92 2.07 2.26
0.5 of the way from B to Γ: -2.00 -1.65 -1.48 -1.10 -0.86 -0.65 -0.59 -0.16 0.26 0.39 1.30 1.48 1.63 1.79 2.03 2.20
0.75 of the way from B to Γ: -1.90 -1.77 -1.73 -1.12 -0.89 -0.69 -0.52 -0.23 0.34 0.60 1.27 1.34 1.73 1.92 1.98 2.13
0.25 of the way from Γ to A: -1.99 -1.77 -1.59 -1.12 -0.90 -0.72 -0.50 -0.22 0.46 0.66 1.13 1.33 1.64 1.93 1.97 2.12
0.5 of the way from Γ to A: -1.91 -1.54 -1.45 -1.10 -0.86 -0.69 -0.51 -0.12 0.32 0.67 1.25 1.29 1.38 1.82 2.01 2.07
0.75 of the way from Γ to A: -1.77 -1.42 -1.30 -1.08 -0.85 -0.65 -0.51 -0.06 0.21 0.56 1.22 1.33 1.42 1.74 1.89 2.00
0.25 of the way from A to E: -1.80 -1.70 -1.44 -1.12 -0.83 -0.69 -0.50 -0.10 0.48 0.58 1.13 1.41 1.41 2.10 2.19 2.47
0.5 of the way from A to E: -1.99 -1.68 -1.42 -1.29 -1.07 -0.87 -0.61 0.11 0.53 0.78 1.30 1.41 1.71 2.12 2.52 2.87
0.75 of the way from A to E: -1.98 -1.69 -1.43 -1.30 -1.04 -0.91 -0.66 -0.19 0.55 0.75 1.36 1.38 1.71 2.11 2.65 3.02
0.25 of the way from E to Z: -1.82 -1.82 -1.46 -1.46 -1.03 -1.03 -0.43 -0.43 0.46 0.46 1.42 1.42 1.95 1.95 2.81 2.81
0.5 of the way from E to Z: -1.86 -1.86 -1.62 -1.62 -1.21 -1.21 -0.61 -0.61 0.65 0.65 1.59 1.59 1.92 1.92 2.84 2.84
0.75 of the way from E to Z: -1.91 -1.91 -1.69 -1.69 -1.30 -1.30 -0.82 -0.82 0.77 0.77 1.60 1.60 2.12 2.12 2.81 2.81
0.25 of the way from Z to C_2: -1.93 -1.93 -1.70 -1.70 -1.22 -1.22 -0.83 -0.83 0.75 0.75 1.56 1.56 2.23 2.23 2.78 2.78
0.5 of the way from Z to C_2: -1.95 -1.95 -1.60 -1.60 -1.08 -1.08 -0.65 -0.65 0.61 0.61 1.45 1.45 2.14 2.14 2.87 2.87
0.75 of the way from Z to C_2: -1.74 -1.74 -1.51 -1.51 -0.92 -0.92 -0.51 -0.51 0.47 0.47 1.34 1.34 1.98 1.98 2.99 2.99
0.25 of the way from C_2 to Y_2: -1.84 -1.75 -1.51 -1.30 -0.85 -0.75 -0.53 -0.44 0.58 0.67 1.25 1.26 1.82 2.19 2.81 2.90
0.5 of the way from C_2 to Y_2: -1.68 -1.51 -1.34 -1.09 -1.02 -0.86 -0.65 -0.17 0.76 0.81 1.23 1.46 1.53 2.11 2.66 2.73
0.75 of the way from C_2 to Y_2: -1.83 -1.70 -1.26 -1.24 -0.92 -0.77 -0.35 -0.12 0.40 0.50 1.37 1.37 1.58 1.76 2.08 2.36
0.25 of the way from Y_2 to Γ: -1.97 -1.70 -1.56 -1.44 -0.94 -0.66 -0.47 -0.20 0.28 0.51 1.22 1.38 1.49 1.73 2.08 2.18
0.5 of the way from Y_2 to Γ: -1.99 -1.74 -1.63 -1.27 -0.89 -0.74 -0.62 -0.04 0.33 0.59 1.25 1.26 1.55 1.83 2.03 2.15
0.75 of the way from Y_2 to Γ: -2.02 -1.94 -1.64 -1.15 -0.83 -0.79 -0.66 -0.11 0.46 0.63 1.13 1.33 1.71 1.86 2.04 2.12
The bands nearest the valence top, in eV from it, for the down spin:
Γ: -2.22 -2.13 -1.63 -1.35 -1.17 -1.07 -0.74 -0.41 0.43 0.62 1.05 1.25 1.77 1.79 2.00 2.02
Z: -2.53 -2.53 -2.10 -2.10 -1.72 -1.72 -1.33 -1.33 0.80 0.80 1.43 1.43 2.04 2.04 2.24 2.24
D: -2.31 -2.31 -2.04 -2.04 -1.62 -1.62 -1.28 -1.28 0.63 0.63 1.39 1.39 1.95 1.95 2.23 2.23
B: -2.29 -2.02 -1.32 -1.31 -1.06 -0.88 -0.86 -0.64 0.32 0.70 0.98 1.02 1.85 1.86 1.89 1.93
A: -2.02 -1.94 -1.47 -1.22 -1.07 -0.92 -0.90 -0.25 0.17 0.36 1.24 1.30 1.35 1.63 1.76 1.77
E: -2.56 -2.56 -1.83 -1.83 -1.30 -1.30 -0.84 -0.84 0.28 0.28 1.25 1.25 1.65 1.65 2.12 2.12
C_2: -2.53 -2.53 -1.80 -1.80 -1.48 -1.48 -0.79 -0.79 0.26 0.26 1.18 1.18 1.83 1.83 2.13 2.13
Y_2: -1.97 -1.89 -1.65 -1.56 -1.25 -1.00 -0.95 -0.42 0.22 0.28 1.23 1.35 1.44 1.73 1.86 1.96
0.25 of the way from Γ to Z: -2.07 -1.93 -1.73 -1.62 -1.12 -0.87 -0.75 -0.50 0.44 0.56 1.22 1.40 1.87 1.92 1.96 2.07
0.5 of the way from Γ to Z: -2.29 -2.04 -1.72 -1.60 -1.38 -1.01 -1.01 -0.62 0.52 0.52 1.53 1.61 1.87 2.03 2.04 2.29
0.75 of the way from Γ to Z: -2.50 -2.42 -1.91 -1.83 -1.59 -1.59 -1.29 -0.80 0.52 0.54 1.51 1.65 2.02 2.11 2.11 2.37
0.25 of the way from Z to D: -2.48 -2.48 -2.10 -2.10 -1.66 -1.66 -1.21 -1.21 0.56 0.56 1.53 1.53 2.02 2.02 2.23 2.23
0.5 of the way from Z to D: -2.44 -2.44 -2.08 -2.08 -1.63 -1.63 -1.00 -1.00 0.30 0.30 1.55 1.55 1.97 1.97 2.25 2.25
0.75 of the way from Z to D: -2.38 -2.38 -2.06 -2.06 -1.62 -1.62 -1.12 -1.12 0.44 0.44 1.45 1.45 1.95 1.95 2.27 2.27
0.25 of the way from D to B: -2.47 -2.34 -2.08 -1.70 -1.56 -1.41 -1.26 -0.73 0.37 0.49 1.37 1.61 1.92 2.01 2.21 2.34
0.5 of the way from D to B: -2.38 -2.32 -1.67 -1.66 -1.22 -1.10 -0.90 -0.88 0.51 0.63 1.34 1.64 1.92 2.05 2.14 2.37
0.75 of the way from D to B: -2.01 -1.92 -1.68 -1.55 -1.21 -1.17 -0.77 -0.65 0.54 0.58 1.41 1.46 1.84 2.00 2.00 2.21
0.25 of the way from B to Γ: -2.31 -2.00 -1.44 -1.29 -1.18 -0.95 -0.68 -0.53 0.23 0.52 1.05 1.31 1.76 1.82 1.89 1.98
0.5 of the way from B to Γ: -2.22 -2.02 -1.65 -1.34 -1.23 -0.97 -0.56 -0.44 0.21 0.36 1.30 1.41 1.65 1.81 1.89 2.02
0.75 of the way from B to Γ: -2.28 -1.93 -1.75 -1.35 -1.17 -1.07 -0.64 -0.42 0.27 0.55 1.19 1.31 1.72 1.82 1.93 2.04
0.25 of the way from Γ to A: -2.31 -2.05 -1.64 -1.32 -1.16 -1.07 -0.68 -0.45 0.38 0.63 1.08 1.22 1.68 1.82 1.90 2.07
0.5 of the way from Γ to A: -2.45 -1.89 -1.63 -1.28 -1.10 -1.06 -0.56 -0.51 0.27 0.59 1.14 1.16 1.48 1.74 1.88 1.99
0.75 of the way from Γ to A: -2.26 -1.80 -1.57 -1.24 -1.09 -1.02 -0.70 -0.34 0.18 0.47 1.16 1.23 1.38 1.70 1.83 1.85
0.25 of the way from A to E: -2.12 -2.04 -1.63 -1.29 -1.15 -1.12 -0.72 -0.48 0.39 0.43 1.15 1.37 1.41 1.85 1.97 2.13
0.5 of the way from A to E: -2.24 -2.12 -1.70 -1.63 -1.38 -1.17 -0.90 -0.63 0.51 0.70 1.24 1.32 1.61 1.90 2.04 2.18
0.75 of the way from A to E: -2.50 -2.35 -1.91 -1.78 -1.35 -1.17 -1.00 -0.88 0.43 0.63 1.23 1.32 1.61 1.80 2.12 2.15
0.25 of the way from E to Z: -2.44 -2.44 -1.83 -1.83 -1.43 -1.43 -0.93 -0.93 0.35 0.35 1.36 1.36 1.67 1.67 2.12 2.12
0.5 of the way from E to Z: -2.34 -2.34 -1.87 -1.87 -1.67 -1.67 -1.12 -1.12 0.52 0.52 1.49 1.49 1.80 1.80 2.13 2.13
0.75 of the way from E to Z: -2.40 -2.40 -2.05 -2.05 -1.72 -1.72 -1.28 -1.28 0.71 0.71 1.47 1.47 1.99 1.99 2.18 2.18
0.25 of the way from Z to C_2: -2.47 -2.47 -2.08 -2.08 -1.69 -1.69 -1.29 -1.29 0.72 0.72 1.42 1.42 2.03 2.03 2.23 2.23
0.5 of the way from Z to C_2: -2.41 -2.41 -1.97 -1.97 -1.64 -1.64 -1.12 -1.12 0.54 0.54 1.35 1.35 1.98 1.98 2.19 2.19
0.75 of the way from Z to C_2: -2.47 -2.47 -1.84 -1.84 -1.54 -1.54 -0.89 -0.89 0.34 0.34 1.24 1.24 1.89 1.89 2.14 2.14
0.25 of the way from C_2 to Y_2: -2.46 -2.38 -1.83 -1.81 -1.49 -1.34 -0.92 -0.78 0.56 0.57 1.14 1.23 1.51 2.01 2.03 2.17
0.5 of the way from C_2 to Y_2: -2.19 -2.08 -1.64 -1.54 -1.12 -1.12 -0.97 -0.72 0.63 0.69 1.21 1.44 1.46 1.79 2.01 2.10
0.75 of the way from C_2 to Y_2: -2.27 -1.92 -1.61 -1.38 -1.06 -1.00 -0.65 -0.63 0.40 0.45 1.25 1.28 1.42 1.79 1.82 1.98
0.25 of the way from Y_2 to Γ: -2.14 -1.78 -1.68 -1.54 -1.32 -0.98 -0.84 -0.38 0.21 0.31 1.19 1.33 1.48 1.76 1.85 1.97
0.5 of the way from Y_2 to Γ: -2.26 -1.82 -1.72 -1.36 -1.33 -1.04 -0.75 -0.36 0.26 0.43 1.19 1.28 1.56 1.82 1.84 2.00
0.75 of the way from Y_2 to Γ: -2.18 -2.04 -1.66 -1.35 -1.19 -1.09 -0.74 -0.40 0.36 0.58 1.08 1.28 1.70 1.81 1.91 2.03
The density of states per eV and atom, smeared by 0.1 eV, against the energy in eV from the valence top. An orbital's share counts only what lies in the atoms' spheres. Energies with no states are left out. Columns: total, F p, Mn d, As p, Te p, up, down.
-8.0: 0.22 0.13 0.02 0.00 0.00 0.22 0.00
-7.8: 0.12 0.08 0.01 0.00 0.00 0.12 0.00
-7.6: 0.18 0.12 0.01 0.00 0.00 0.06 0.12
-7.4: 0.48 0.31 0.03 0.00 0.00 0.22 0.26
-7.2: 0.09 0.06 0.00 0.00 0.00 0.02 0.07
-7.0: 0.17 0.11 0.01 0.00 0.00 0.03 0.13
-6.8: 0.30 0.19 0.03 0.00 0.00 0.17 0.13
-6.6: 0.42 0.24 0.04 0.00 0.01 0.41 0.01
-6.4: 0.51 0.31 0.04 0.00 0.02 0.44 0.08
-6.2: 0.56 0.33 0.02 0.01 0.03 0.14 0.43
-6.0: 0.54 0.34 0.01 0.01 0.03 0.10 0.44
-5.8: 0.47 0.25 0.01 0.01 0.05 0.20 0.27
-5.6: 0.47 0.16 0.01 0.02 0.09 0.19 0.28
-5.4: 0.48 0.11 0.01 0.03 0.11 0.22 0.26
-5.2: 0.49 0.06 0.01 0.05 0.13 0.23 0.26
-5.0: 0.45 0.03 0.01 0.06 0.12 0.22 0.24
-4.8: 0.49 0.02 0.01 0.05 0.14 0.28 0.21
-4.6: 0.65 0.02 0.03 0.06 0.20 0.34 0.31
-4.4: 0.63 0.02 0.05 0.06 0.19 0.35 0.28
-4.2: 0.63 0.01 0.07 0.06 0.18 0.38 0.25
-4.0: 0.74 0.01 0.12 0.06 0.20 0.46 0.28
-3.8: 0.73 0.01 0.15 0.06 0.19 0.46 0.26
-3.6: 1.00 0.02 0.30 0.07 0.23 0.62 0.38
-3.4: 1.10 0.02 0.49 0.06 0.19 0.81 0.29
-3.2: 1.06 0.03 0.46 0.06 0.18 0.76 0.30
-3.0: 1.03 0.04 0.42 0.05 0.19 0.74 0.29
-2.8: 0.84 0.03 0.21 0.05 0.21 0.54 0.30
-2.6: 0.65 0.02 0.11 0.05 0.18 0.38 0.28
-2.4: 0.69 0.02 0.09 0.05 0.21 0.39 0.30
-2.2: 0.58 0.02 0.07 0.03 0.18 0.32 0.25
-2.0: 0.52 0.02 0.07 0.02 0.17 0.24 0.28
-1.8: 0.68 0.03 0.09 0.02 0.23 0.40 0.29
-1.6: 0.79 0.03 0.09 0.02 0.28 0.40 0.39
-1.4: 0.62 0.02 0.05 0.02 0.24 0.31 0.31
-1.2: 0.61 0.01 0.04 0.01 0.25 0.29 0.32
-1.0: 0.58 0.01 0.03 0.02 0.24 0.28 0.31
-0.8: 0.53 0.01 0.04 0.01 0.22 0.33 0.20
-0.6: 0.49 0.01 0.04 0.01 0.21 0.32 0.17
-0.4: 0.28 0.00 0.02 0.01 0.11 0.19 0.09
-0.2: 0.13 0.00 0.02 0.00 0.05 0.12 0.01
0.0: 0.07 0.00 0.01 0.00 0.03 0.06 0.00
0.2: 0.14 0.00 0.00 0.01 0.05 0.05 0.09
0.4: 0.48 0.00 0.01 0.05 0.18 0.21 0.27
0.6: 0.48 0.00 0.01 0.04 0.18 0.27 0.21
0.8: 0.29 0.00 0.01 0.02 0.11 0.15 0.13
1.0: 0.15 0.00 0.00 0.02 0.05 0.08 0.07
1.2: 0.45 0.00 0.02 0.07 0.13 0.18 0.27
1.4: 0.65 0.00 0.03 0.10 0.19 0.32 0.33
1.6: 0.45 0.00 0.03 0.07 0.13 0.20 0.24
1.8: 0.53 0.00 0.08 0.08 0.13 0.21 0.32
2.0: 0.86 0.00 0.23 0.11 0.17 0.27 0.59
2.2: 0.96 0.01 0.32 0.10 0.17 0.29 0.67
2.4: 0.89 0.01 0.38 0.07 0.13 0.22 0.67
2.6: 0.91 0.01 0.38 0.07 0.15 0.25 0.66
2.8: 0.91 0.01 0.34 0.07 0.18 0.30 0.62
3.0: 0.75 0.01 0.24 0.08 0.16 0.24 0.50
3.2: 0.65 0.01 0.22 0.07 0.14 0.17 0.49
3.4: 0.64 0.01 0.22 0.07 0.13 0.17 0.46
3.6: 0.33 0.01 0.15 0.03 0.05 0.06 0.27
3.8: 0.24 0.01 0.06 0.02 0.04 0.08 0.16
4.0: 0.21 0.00 0.03 0.02 0.04 0.09 0.11
4.2: 0.17 0.00 0.00 0.01 0.02 0.12 0.05

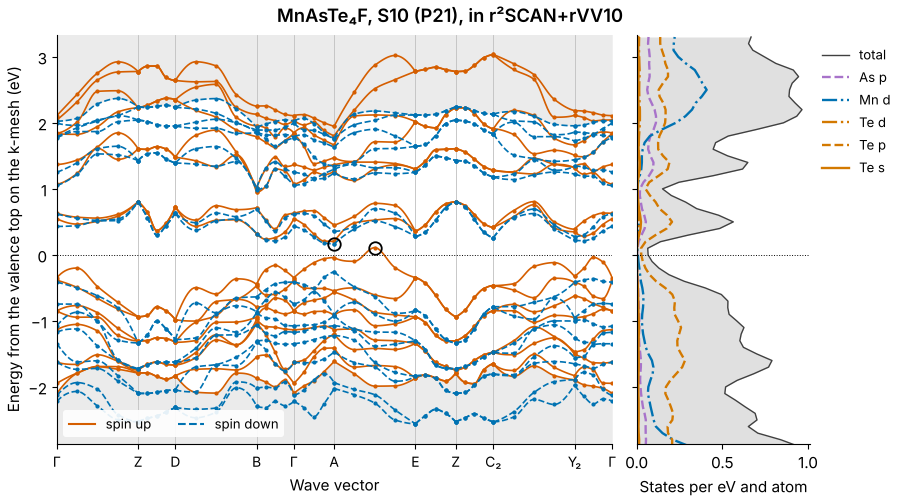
Bands and density of states of S10, in its cell of 14 atoms. The gap is 0.06 eV and indirect. The valence top lies between A and E with most weight on Te p, and the conduction bottom at A with most on Te p. Dots are calculated levels and lines join them in order of energy; only 16 bands round the valence top were kept for each spin, and any others lie in the grey areas. Rings mark the band edges.

S101, an ordered state, has 42 atoms in the cell that was calculated.
Relaxed:
P1; a 4.097, b 13.885, c 20.427, α 105.4, β 90.7, γ 90.9
Mn 0.515 0.300 0.332
Mn 0.013 0.386 0.229
Mn 0.509 0.966 0.650
Mn 0.013 0.092 0.574
Mn 0.559 0.664 0.984
Mn 0.056 0.753 0.881
Te 0.510 0.164 0.416
Te 0.044 0.207 0.126
Te 0.512 0.856 0.322
Te 0.522 0.496 0.422
Te 0.029 0.568 0.341
Te 0.533 0.347 0.641
Te 0.018 0.258 0.515
Te 0.521 0.107 0.215
Te 0.457 0.802 0.708
Te 0.012 0.914 0.461
Te 0.042 0.543 0.577
Te 0.525 0.129 0.770
Te 0.025 0.238 0.717
Te 0.529 0.029 0.956
Te 0.023 0.900 0.812
Te 0.456 0.806 0.522
Te 0.947 0.623 0.092
Te 0.053 0.560 0.784
Te 0.040 0.230 0.929
Te 0.524 0.833 0.095
Te 0.039 0.932 0.026
Te 0.513 0.636 0.247
Te 0.670 0.463 0.129
Te 0.548 0.467 0.891
As 0.023 0.054 0.286
As 0.009 0.873 0.236
As 0.008 0.734 0.601
As 0.549 0.547 0.685
As 0.054 0.427 0.969
As 0.565 0.220 0.029
F 0.013 0.305 0.308
F 0.510 0.369 0.250
F 0.007 0.985 0.635
F 0.513 0.075 0.589
F 0.064 0.676 0.956
F 0.558 0.746 0.907
Mn has 6 Te/F at 2.09–3.33 Å; As has 2 to 5 Te at 2.57–3.01 Å (uncounted ones from 3.09); As–As contacts of 2.45 Å; Te–Te contacts of 2.77–3.18 Å.
By those neighbours, the Mn polyhedra share corners and edges with one another and form chains; the As polyhedra share corners and edges with one another and form chains. All the bonds between cations and anions together form isolated groups and chains.
Volume 26.67 Å³/atom. Energy +25.4 meV/atom above DFT's lowest, where the learned potential had +26.0 above its own lowest of these.
On the final k-mesh, 8×3×2, the largest force is 0.067 eV/Å.
It is a metal, with 0.199 states per eV and atom at the Fermi level (0.135 up and 0.064 down), whose weight in the atoms' spheres is 68% Te p, 11% Mn d, 10% As p and 4% Te s.
The net moment's size is 28.74 μB for the 42 atoms, with F 0.09, Mn 4.26 to 4.36 and Te -0.09 to 0.03 in the atoms' spheres.
The relaxation and the bands in r²SCAN+rVV10 took 313.3 CPU core-hours.

S15, an ordered state, has 14 atoms in the cell that was calculated.
Its relaxation, from the learned potential's structure, with the volume in Å³/atom, the pressure in GPa, the largest force in eV/Å and the energy in meV/atom above the last step's:
26.165 +1.03 0.290 +7.63
26.692 +0.45 0.283 +6.34
26.703 -0.02 0.073 +3.76
26.636 +0.03 0.074 +3.49
26.604 +0.12 0.049 +3.23
26.700 -0.02 0.053 +3.18
26.661 +0.02 0.024 +2.99
26.631 +0.08 0.017 +2.96
26.631 +0.10 0.122 +0.58
27.167 -0.41 0.125 +1.62
26.604 +0.06 0.076 +0.15
26.615 +0.07 0.043 +0.08
26.624 +0.06 0.013 0.00
Relaxed:
P1; a 4.144, b 7.974, c 11.705, α 88.0, β 81.6, γ 76.9
Mn 0.409 0.907 0.074
Mn 0.069 0.569 0.044
Te 0.233 0.986 0.321
Te 0.511 0.279 0.559
Te 0.161 0.632 0.804
Te 0.897 0.207 0.833
Te 0.580 0.914 0.821
Te 0.969 0.235 0.065
Te 0.011 0.517 0.311
Te 0.304 0.822 0.533
As 0.616 0.257 0.332
As 0.983 0.554 0.537
F 0.521 0.635 0.066
F 0.928 0.834 0.081
Mn has 6 Te/F at 2.10–3.13 Å; As has 4 or 5 Te at 2.64–3.13 Å; Te–Te contacts of 2.79–3.17 Å.
By those neighbours, the Mn polyhedra share corners and edges with one another and form sheets; the As polyhedra share corners and edges with one another and form chains. All the bonds between cations and anions together form isolated groups and sheets.

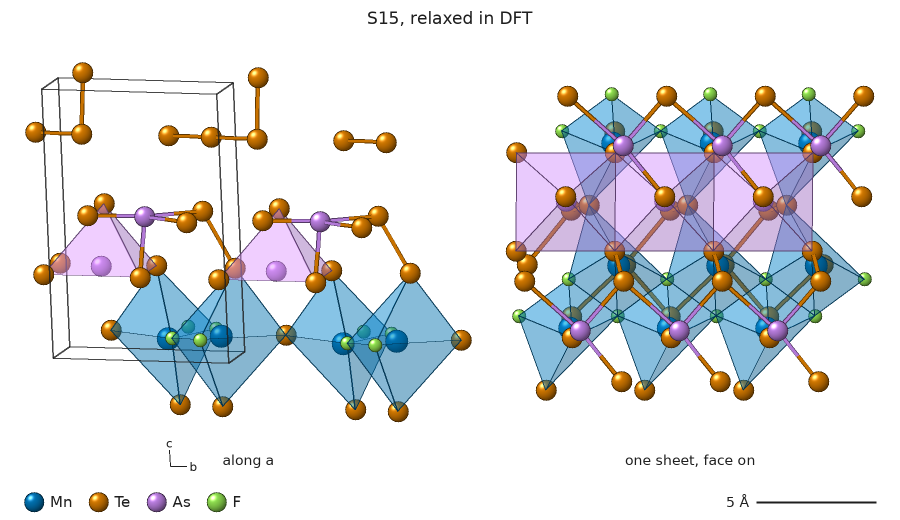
S15, relaxed in DFT, seen along a (left) and as one sheet, face on (right), with its conventional cell outlined. Polyhedra are drawn round Mn and As where four to nine neighbours enclose it.

Volume 26.62 Å³/atom. Energy +19.4 meV/atom above DFT's lowest, where the learned potential had +16.6 above its own lowest of these.
On the final k-mesh, 6×3×2, the largest force is 0.013 eV/Å.
The gap is 0.31 eV, and the smallest direct one 0.45 eV.
The valence top lies at V in the up spin, and is, by the weights at the k-mesh's own edge, 79% Te p and 10% Mn d. Its inverse masses along x, y and z are 0.13, 1.08 and 0.41 per electron mass.
The conduction bottom lies at 0.25 of the way from Γ to T in the up spin, and is, by the weights at the k-mesh's own edge, 63% Te p, 17% As p, 9% Te s and 4% Te d. Its inverse masses along x, y and z are -0.15, 0.69 and 4.81 per electron mass.
The net moment's size is 10.00 μB for the 14 atoms, with F 0.09 and Mn 4.35 in the atoms' spheres.
The relaxation and the bands in r²SCAN+rVV10 took 37.96 CPU core-hours.
The bands nearest the valence top, in eV from it, for the up spin:
Γ: -1.60 -1.53 -1.34 -1.13 -0.66 -0.31 -0.13 -0.07 0.38 1.37 1.55 1.75 2.08 2.13 2.35 2.75
X: -1.53 -1.44 -1.23 -0.97 -0.74 -0.60 -0.36 -0.15 0.72 1.34 1.67 1.78 1.96 2.01 2.42 2.79
Y: -1.21 -0.91 -0.82 -0.80 -0.58 -0.48 -0.29 -0.25 0.67 1.12 1.29 1.36 1.58 1.91 1.96 2.35
Z: -1.69 -1.57 -1.30 -1.27 -0.91 -0.80 -0.62 -0.50 0.72 1.08 1.74 2.02 2.11 2.27 2.73 2.90
R: -1.84 -1.67 -1.41 -1.23 -1.15 -0.87 -0.86 -0.80 0.92 1.35 1.66 1.80 2.10 2.28 2.53 3.02
T: -1.87 -1.73 -1.49 -1.24 -1.07 -0.97 -0.93 -0.30 0.89 0.98 1.56 1.90 2.15 2.25 2.91 3.02
U: -1.83 -1.55 -1.38 -1.16 -1.06 -0.99 -0.66 -0.48 1.01 1.34 1.54 2.00 2.09 2.27 2.39 2.77
V: -1.31 -1.03 -0.92 -0.79 -0.65 -0.37 -0.28 0.06 0.94 1.17 1.34 1.57 1.77 1.97 2.00 2.35
0.25 of the way from Γ to X: -1.62 -1.49 -1.34 -1.11 -0.66 -0.29 -0.20 -0.09 0.45 1.37 1.53 1.74 2.03 2.09 2.40 2.75
0.5 of the way from Γ to X: -1.60 -1.44 -1.32 -1.06 -0.67 -0.39 -0.28 -0.08 0.59 1.36 1.53 1.74 1.95 2.04 2.47 2.75
0.75 of the way from Γ to X: -1.55 -1.44 -1.25 -1.00 -0.73 -0.53 -0.32 -0.12 0.70 1.34 1.62 1.76 1.92 2.03 2.47 2.77
0.25 of the way from Y to Γ: -1.32 -1.01 -0.94 -0.63 -0.58 -0.45 -0.41 -0.15 0.61 1.20 1.36 1.44 1.62 1.74 2.13 2.49
0.5 of the way from Y to Γ: -1.53 -1.14 -1.00 -0.94 -0.59 -0.36 -0.27 -0.11 0.52 1.31 1.47 1.55 1.75 1.81 2.35 2.52
0.75 of the way from Y to Γ: -1.66 -1.36 -1.23 -1.07 -0.64 -0.32 -0.15 -0.10 0.43 1.38 1.50 1.67 1.99 2.05 2.35 2.65
0.25 of the way from Γ to Z: -1.51 -1.31 -1.19 -0.89 -0.55 -0.42 -0.30 -0.12 0.37 1.16 1.34 1.84 2.04 2.23 2.31 2.60
0.5 of the way from Γ to Z: -1.51 -1.38 -1.18 -0.93 -0.71 -0.49 -0.38 -0.18 0.51 1.13 1.50 1.79 1.92 2.11 2.42 2.55
0.75 of the way from Γ to Z: -1.69 -1.49 -1.34 -1.12 -0.89 -0.68 -0.56 -0.40 0.67 1.20 1.65 1.95 2.04 2.39 2.52 2.58
0.25 of the way from R to Γ: -1.74 -1.60 -1.46 -1.12 -1.06 -0.79 -0.70 -0.48 0.88 1.33 1.69 1.82 2.01 2.23 2.62 2.71
0.5 of the way from R to Γ: -1.59 -1.27 -1.16 -0.95 -0.75 -0.55 -0.36 -0.12 0.64 1.25 1.66 1.75 1.88 2.10 2.25 2.55
0.75 of the way from R to Γ: -1.62 -1.29 -1.08 -0.86 -0.54 -0.37 -0.27 -0.15 0.45 1.19 1.34 1.79 2.09 2.18 2.32 2.58
0.25 of the way from Γ to T: -1.62 -1.28 -1.12 -0.83 -0.51 -0.37 -0.26 -0.08 0.37 1.20 1.33 1.76 2.10 2.21 2.29 2.57
0.5 of the way from Γ to T: -1.54 -1.29 -1.09 -0.97 -0.65 -0.47 -0.30 -0.10 0.49 1.23 1.57 1.72 1.88 2.13 2.31 2.58
0.75 of the way from Γ to T: -1.82 -1.67 -1.30 -1.22 -0.98 -0.90 -0.59 -0.27 0.80 1.15 1.62 1.87 2.10 2.27 2.46 2.78
0.25 of the way from U to Γ: -1.66 -1.53 -1.35 -1.22 -0.93 -0.77 -0.57 -0.36 0.95 1.22 1.65 1.85 2.04 2.22 2.47 2.57
0.5 of the way from U to Γ: -1.54 -1.40 -1.18 -0.92 -0.74 -0.46 -0.39 -0.19 0.63 1.12 1.44 1.80 1.93 2.02 2.37 2.56
0.75 of the way from U to Γ: -1.52 -1.32 -1.16 -0.88 -0.52 -0.42 -0.29 -0.16 0.41 1.16 1.35 1.80 2.00 2.17 2.33 2.62
0.25 of the way from Γ to V: -1.67 -1.32 -1.24 -1.05 -0.67 -0.36 -0.27 -0.07 0.56 1.37 1.49 1.65 1.99 2.08 2.42 2.65
0.5 of the way from Γ to V: -1.53 -1.15 -0.98 -0.87 -0.84 -0.48 -0.31 0.00 0.78 1.30 1.43 1.56 1.77 2.03 2.33 2.50
0.75 of the way from Γ to V: -1.34 -1.04 -1.01 -0.88 -0.59 -0.41 -0.36 0.04 0.91 1.23 1.37 1.55 1.74 1.95 2.12 2.40
The bands nearest the valence top, in eV from it, for the down spin:
Γ: -1.80 -1.60 -1.50 -1.22 -0.98 -0.72 -0.37 -0.23 0.38 1.33 1.51 1.65 1.71 2.10 2.19 2.25
X: -1.67 -1.58 -1.41 -1.22 -0.96 -0.61 -0.51 -0.17 0.50 1.37 1.46 1.66 1.73 1.91 2.07 2.16
Y: -1.58 -1.27 -1.01 -0.86 -0.80 -0.63 -0.38 -0.24 0.56 1.01 1.18 1.27 1.45 1.69 1.88 2.11
Z: -2.37 -2.29 -1.91 -1.70 -1.27 -1.05 -0.82 -0.56 0.60 0.88 1.55 1.88 1.91 2.08 2.15 2.33
R: -2.25 -2.21 -1.91 -1.63 -1.49 -1.23 -0.87 -0.82 0.71 0.97 1.36 1.63 1.73 2.03 2.17 2.28
T: -2.26 -2.20 -1.98 -1.54 -1.45 -1.33 -1.02 -0.90 0.63 0.86 1.42 1.80 1.97 2.13 2.20 2.28
U: -2.23 -2.08 -1.87 -1.46 -1.27 -1.08 -0.93 -0.63 0.81 0.96 1.35 1.67 1.94 2.05 2.17 2.29
V: -1.35 -1.24 -1.01 -0.81 -0.72 -0.42 -0.35 -0.27 0.85 0.92 1.10 1.25 1.46 1.74 1.93 2.15
0.25 of the way from Γ to X: -1.79 -1.60 -1.51 -1.21 -0.97 -0.71 -0.37 -0.23 0.44 1.34 1.49 1.63 1.72 2.07 2.13 2.21
0.5 of the way from Γ to X: -1.75 -1.60 -1.50 -1.20 -0.96 -0.69 -0.41 -0.21 0.54 1.35 1.46 1.60 1.73 1.94 2.10 2.20
0.75 of the way from Γ to X: -1.70 -1.59 -1.44 -1.20 -0.96 -0.65 -0.47 -0.18 0.53 1.36 1.47 1.64 1.72 1.89 2.08 2.17
0.25 of the way from Y to Γ: -1.60 -1.39 -1.06 -0.97 -0.81 -0.54 -0.46 -0.21 0.53 1.08 1.25 1.35 1.49 1.60 1.98 2.10
0.5 of the way from Y to Γ: -1.77 -1.43 -1.21 -1.09 -0.94 -0.66 -0.35 -0.20 0.47 1.23 1.34 1.48 1.57 1.72 2.09 2.14
0.75 of the way from Y to Γ: -1.77 -1.60 -1.39 -1.19 -0.99 -0.70 -0.36 -0.21 0.41 1.33 1.43 1.58 1.68 2.02 2.11 2.20
0.25 of the way from Γ to Z: -1.65 -1.55 -1.32 -1.18 -0.85 -0.63 -0.41 -0.32 0.40 1.10 1.27 1.59 1.80 1.98 2.22 2.25
0.5 of the way from Γ to Z: -1.90 -1.62 -1.42 -1.18 -0.93 -0.76 -0.55 -0.24 0.50 0.98 1.38 1.65 1.79 1.82 2.15 2.19
0.75 of the way from Γ to Z: -2.21 -2.11 -1.68 -1.52 -1.29 -0.93 -0.71 -0.50 0.62 0.96 1.52 1.80 1.91 1.98 2.17 2.24
0.25 of the way from R to Γ: -2.16 -2.07 -1.69 -1.60 -1.50 -1.04 -0.76 -0.50 0.78 0.96 1.39 1.62 1.80 1.95 2.13 2.26
0.5 of the way from R to Γ: -1.82 -1.67 -1.57 -1.15 -1.00 -0.73 -0.39 -0.14 0.54 1.11 1.47 1.57 1.67 1.79 1.92 2.19
0.75 of the way from R to Γ: -1.73 -1.52 -1.34 -1.07 -0.89 -0.53 -0.45 -0.21 0.41 1.14 1.26 1.59 1.79 2.03 2.08 2.25
0.25 of the way from Γ to T: -1.71 -1.48 -1.35 -1.07 -0.90 -0.55 -0.44 -0.21 0.39 1.14 1.28 1.60 1.79 2.00 2.12 2.24
0.5 of the way from Γ to T: -1.84 -1.62 -1.50 -1.16 -1.00 -0.66 -0.48 -0.14 0.47 1.07 1.45 1.59 1.70 1.88 2.02 2.23
0.75 of the way from Γ to T: -2.20 -2.02 -1.77 -1.55 -1.39 -1.03 -0.88 -0.58 0.63 1.04 1.39 1.78 1.95 2.00 2.15 2.26
0.25 of the way from U to Γ: -2.22 -2.01 -1.69 -1.42 -1.16 -0.93 -0.73 -0.51 0.69 1.02 1.44 1.63 1.84 1.97 2.13 2.25
0.5 of the way from U to Γ: -1.87 -1.55 -1.52 -1.20 -0.87 -0.72 -0.47 -0.24 0.51 1.00 1.30 1.64 1.71 1.84 2.01 2.16
0.75 of the way from U to Γ: -1.65 -1.56 -1.27 -1.20 -0.83 -0.62 -0.39 -0.31 0.39 1.10 1.26 1.60 1.77 1.97 2.17 2.25
0.25 of the way from Γ to V: -1.80 -1.53 -1.45 -1.21 -0.97 -0.72 -0.35 -0.21 0.52 1.32 1.40 1.55 1.70 1.98 2.12 2.17
0.5 of the way from Γ to V: -1.79 -1.44 -1.21 -1.02 -0.92 -0.65 -0.36 -0.18 0.73 1.15 1.32 1.45 1.53 1.76 2.07 2.14
0.75 of the way from Γ to V: -1.56 -1.29 -1.10 -0.90 -0.64 -0.52 -0.41 -0.24 0.81 0.99 1.19 1.35 1.47 1.65 2.02 2.12
The density of states per eV and atom, smeared by 0.1 eV, against the energy in eV from the valence top. An orbital's share counts only what lies in the atoms' spheres. Energies with no states are left out. Columns: total, F p, Mn d, As p, Te p, up, down.
-8.0: 0.23 0.13 0.02 0.00 0.00 0.22 0.01
-7.8: 0.11 0.07 0.01 0.00 0.00 0.10 0.01
-7.6: 0.19 0.13 0.01 0.00 0.00 0.05 0.14
-7.4: 0.46 0.30 0.03 0.00 0.00 0.22 0.24
-7.2: 0.08 0.06 0.00 0.00 0.00 0.03 0.06
-7.0: 0.15 0.10 0.01 0.00 0.00 0.03 0.12
-6.8: 0.29 0.19 0.03 0.00 0.00 0.14 0.14
-6.6: 0.36 0.22 0.03 0.00 0.01 0.35 0.01
-6.4: 0.48 0.31 0.04 0.00 0.01 0.45 0.03
-6.2: 0.43 0.28 0.02 0.00 0.01 0.16 0.26
-6.0: 0.64 0.44 0.02 0.00 0.01 0.13 0.51
-5.8: 0.45 0.32 0.01 0.00 0.01 0.12 0.33
-5.6: 0.22 0.14 0.00 0.00 0.01 0.06 0.17
-5.4: 0.36 0.10 0.01 0.03 0.07 0.18 0.18
-5.2: 0.46 0.03 0.01 0.05 0.13 0.23 0.23
-5.0: 0.49 0.02 0.01 0.06 0.14 0.23 0.26
-4.8: 0.53 0.02 0.02 0.05 0.16 0.32 0.20
-4.6: 0.59 0.02 0.03 0.05 0.18 0.30 0.29
-4.4: 0.59 0.01 0.04 0.05 0.18 0.33 0.26
-4.2: 0.64 0.01 0.07 0.05 0.19 0.36 0.29
-4.0: 0.72 0.01 0.13 0.06 0.19 0.44 0.28
-3.8: 0.74 0.02 0.17 0.06 0.18 0.48 0.26
-3.6: 0.92 0.02 0.31 0.07 0.18 0.66 0.25
-3.4: 1.00 0.02 0.42 0.07 0.16 0.71 0.29
-3.2: 1.01 0.03 0.46 0.06 0.16 0.76 0.25
-3.0: 1.05 0.04 0.42 0.06 0.19 0.72 0.33
-2.8: 0.73 0.03 0.21 0.04 0.17 0.48 0.25
-2.6: 0.62 0.02 0.10 0.05 0.18 0.35 0.27
-2.4: 0.70 0.02 0.08 0.06 0.22 0.34 0.36
-2.2: 0.66 0.02 0.08 0.05 0.21 0.35 0.31
-2.0: 0.67 0.02 0.09 0.04 0.22 0.38 0.29
-1.8: 0.64 0.02 0.09 0.03 0.21 0.37 0.26
-1.6: 0.68 0.02 0.07 0.03 0.24 0.33 0.36
-1.4: 0.66 0.02 0.06 0.02 0.24 0.36 0.30
-1.2: 0.63 0.01 0.05 0.01 0.24 0.34 0.29
-1.0: 0.64 0.01 0.04 0.01 0.26 0.34 0.29
-0.8: 0.54 0.01 0.03 0.01 0.23 0.31 0.22
-0.6: 0.58 0.00 0.02 0.01 0.25 0.31 0.27
-0.4: 0.66 0.00 0.03 0.01 0.29 0.38 0.28
-0.2: 0.37 0.00 0.02 0.01 0.17 0.23 0.14
0.0: 0.10 0.00 0.00 0.00 0.04 0.08 0.02
0.2: 0.01 0.00 0.00 0.00 0.00 0.01 0.00
0.4: 0.09 0.00 0.00 0.01 0.03 0.04 0.05
0.6: 0.22 0.00 0.01 0.02 0.07 0.07 0.15
0.8: 0.23 0.00 0.02 0.02 0.07 0.09 0.15
1.0: 0.34 0.00 0.02 0.02 0.11 0.13 0.21
1.2: 0.46 0.00 0.02 0.05 0.15 0.25 0.22
1.4: 0.46 0.00 0.03 0.06 0.14 0.21 0.25
1.6: 0.56 0.00 0.05 0.07 0.16 0.25 0.31
1.8: 0.74 0.00 0.08 0.12 0.19 0.33 0.40
2.0: 0.84 0.01 0.16 0.11 0.20 0.36 0.48
2.2: 0.95 0.01 0.29 0.11 0.18 0.33 0.62
2.4: 1.16 0.01 0.48 0.10 0.17 0.30 0.86
2.6: 1.03 0.01 0.42 0.09 0.17 0.27 0.76
2.8: 0.79 0.00 0.26 0.08 0.17 0.24 0.55
3.0: 0.65 0.00 0.23 0.07 0.13 0.17 0.48
3.2: 0.60 0.01 0.19 0.08 0.12 0.18 0.42
3.4: 0.61 0.01 0.21 0.07 0.11 0.14 0.46
3.6: 0.48 0.01 0.19 0.04 0.08 0.13 0.35
3.8: 0.38 0.01 0.08 0.05 0.08 0.16 0.22
4.0: 0.33 0.00 0.02 0.05 0.08 0.17 0.16
4.2: 0.19 0.00 0.01 0.02 0.04 0.15 0.04
4.4: 0.10 0.00 0.00 0.00 0.01 0.09 0.01

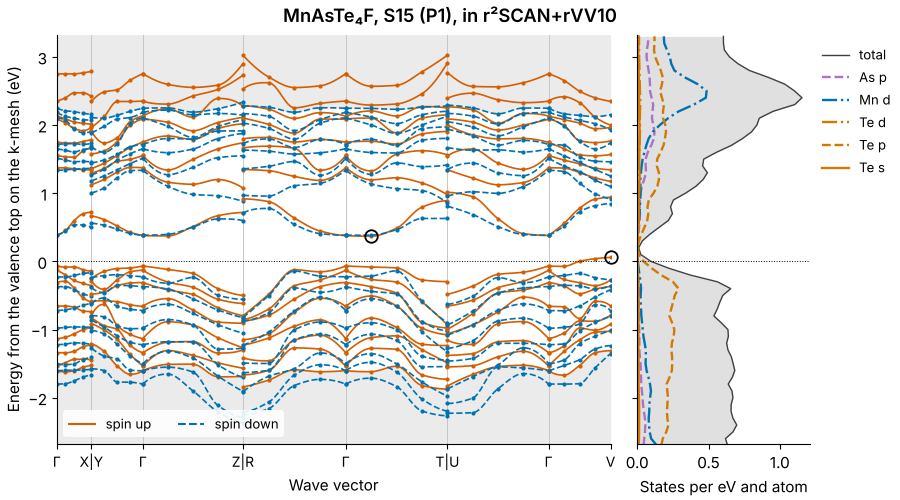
Bands and density of states of S15, in its cell of 14 atoms. The gap is 0.31 eV and indirect. The valence top lies at V with most weight on Te p, and the conduction bottom between Γ and T with most on Te p. Dots are calculated levels and lines join them in order of energy; only 16 bands round the valence top were kept for each spin, and any others lie in the grey areas. Rings mark the band edges.

S2, an ordered state of polymorph S4, has 42 atoms in the cell that was calculated.
Its relaxation, from the learned potential's structure, with the volume in Å³/atom, the pressure in GPa, the largest force in eV/Å and the energy in meV/atom above the last step's:
25.985 +0.95 0.357 +7.47
26.508 +0.30 0.339 +5.27
26.629 +0.12 0.146 +1.52
26.742 +0.12 0.164 +0.69
26.804 +0.02 0.110 +0.36
26.798 -0.01 0.054 +0.25
26.792 +0.01 0.023 +0.20
26.792 +0.11 0.240 +2.41
26.259 +0.56 0.248 +2.77
26.483 +0.26 0.079 +0.36
26.630 -0.10 0.064 +0.11
26.561 -0.02 0.044 +0.04
26.552 +0.01 0.015 0.00
Relaxed:
P1; a 4.159, b 13.605, c 20.458, α 74.5, β 90.0, γ 89.7
Mn 0.518 0.299 0.679
Mn 0.009 0.414 0.764
Mn 0.490 0.965 0.347
Mn 0.996 0.081 0.431
Mn 0.495 0.631 0.013
Mn 0.998 0.747 0.097
Te 0.575 0.143 0.605
Te 0.011 0.222 0.874
Te 0.015 0.875 0.744
Te 0.516 0.469 0.565
Te 0.000 0.572 0.624
Te 0.477 0.338 0.365
Te 0.036 0.234 0.502
Te 0.562 0.119 0.798
Te 0.428 0.809 0.273
Te 0.015 0.891 0.542
Te 0.998 0.542 0.410
Te 0.481 0.134 0.232
Te 0.997 0.238 0.291
Te 0.523 0.003 0.033
Te 0.965 0.898 0.170
Te 0.458 0.786 0.467
Te 0.440 0.476 0.937
Te 0.996 0.555 0.206
Te 0.015 0.205 0.078
Te 0.524 0.801 0.898
Te 0.003 0.905 0.957
Te 0.509 0.671 0.700
Te 0.972 0.567 0.835
Te 0.452 0.450 0.131
As 0.018 0.073 0.717
As 0.488 0.872 0.647
As 0.997 0.739 0.386
As 0.435 0.539 0.311
As 0.996 0.403 0.050
As 0.566 0.204 0.980
F 0.020 0.312 0.698
F 0.509 0.396 0.749
F 0.988 0.979 0.366
F 0.497 0.063 0.416
F 0.993 0.644 0.032
F 0.497 0.728 0.082
Mn has 6 Te/F at 2.12–3.09 Å; As has 4 or 5 Te at 2.59–3.13 Å (uncounted ones from 3.18, among them F); Te–Te contacts of 2.87–3.16 Å.
By those neighbours, the Mn polyhedra share corners and edges with one another and form chains; the As polyhedra share corners and edges with one another and form chains. All the bonds between cations and anions together form sheets.

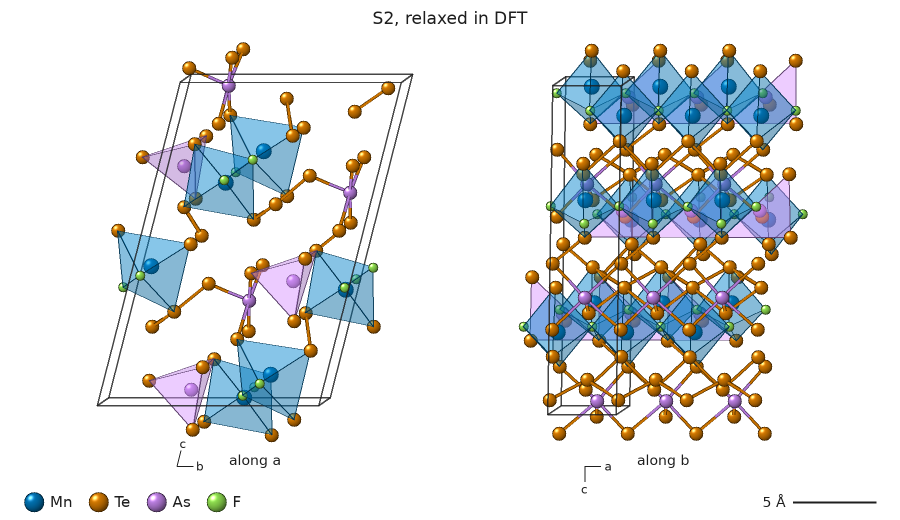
S2, relaxed in DFT, seen along a (left) and along b (right), with its conventional cell outlined. Polyhedra are drawn round Mn and As where four to nine neighbours enclose it.

Volume 26.55 Å³/atom. Energy +5.3 meV/atom above DFT's lowest, where the learned potential had +5.0 above its own lowest of these.
On the final k-mesh, 6×2×2, the largest force is 0.010 eV/Å.
The gap is 0.21 eV, and the smallest direct one 0.29 eV.
The valence top lies at k = (0.000, 0.500, 0.000) in the calculated cell's axes in the up spin, and is, by the weights at the k-mesh's own edge, 70% Te p, 18% Mn d and 4% As p. Its inverse masses along x, y and z are 5.01, 2.63 and 3.62 per electron mass.
The conduction bottom lies at k = (0.000, 0.500, 0.000) in the calculated cell's axes in the down spin, and is, by the weights at the k-mesh's own edge, 63% Te p, 10% As p, 10% Te s, 7% As s and 6% Mn d. Its inverse masses along x, y and z are -5.83, -0.07 and 1.39 per electron mass.
The net moment's size is 30.00 μB for the 42 atoms, with F 0.09 and Mn 4.36 to 4.38 in the atoms' spheres.
The relaxation and the bands in r²SCAN+rVV10 took 11839 s on 60 CPU cores (Intel(R) Xeon(R) Processor).
The density of states per eV and atom, smeared by 0.1 eV, against the energy in eV from the valence top. An orbital's share counts only what lies in the atoms' spheres. Energies with no states are left out. Columns: total, F p, Mn d, As p, Te p, up, down.
-8.0: 0.18 0.11 0.02 0.00 0.00 0.18 0.00
-7.8: 0.09 0.06 0.01 0.00 0.00 0.07 0.02
-7.6: 0.31 0.21 0.01 0.00 0.00 0.12 0.20
-7.4: 0.34 0.22 0.02 0.00 0.00 0.16 0.18
-7.2: 0.17 0.11 0.01 0.00 0.00 0.07 0.10
-7.0: 0.19 0.13 0.02 0.00 0.00 0.09 0.10
-6.8: 0.33 0.22 0.03 0.00 0.00 0.22 0.11
-6.6: 0.50 0.30 0.04 0.00 0.01 0.49 0.01
-6.4: 0.54 0.35 0.03 0.00 0.01 0.33 0.21
-6.2: 0.67 0.43 0.02 0.01 0.02 0.09 0.58
-6.0: 0.53 0.34 0.01 0.01 0.02 0.13 0.39
-5.8: 0.31 0.14 0.00 0.02 0.04 0.13 0.18
-5.6: 0.40 0.10 0.00 0.03 0.09 0.15 0.25
-5.4: 0.32 0.02 0.00 0.03 0.09 0.18 0.14
-5.2: 0.47 0.03 0.01 0.05 0.14 0.26 0.21
-5.0: 0.52 0.02 0.01 0.06 0.15 0.25 0.26
-4.8: 0.52 0.02 0.01 0.06 0.16 0.27 0.25
-4.6: 0.59 0.01 0.03 0.06 0.18 0.33 0.26
-4.4: 0.65 0.01 0.05 0.06 0.20 0.37 0.28
-4.2: 0.69 0.01 0.06 0.06 0.21 0.39 0.30
-4.0: 0.75 0.01 0.11 0.06 0.21 0.43 0.32
-3.8: 0.79 0.01 0.17 0.06 0.20 0.50 0.30
-3.6: 0.89 0.01 0.32 0.05 0.18 0.64 0.25
-3.4: 1.14 0.02 0.51 0.05 0.20 0.85 0.29
-3.2: 1.19 0.04 0.54 0.05 0.20 0.88 0.31
-3.0: 1.07 0.05 0.43 0.05 0.20 0.78 0.29
-2.8: 0.71 0.02 0.15 0.05 0.19 0.43 0.27
-2.6: 0.54 0.01 0.06 0.04 0.17 0.29 0.25
-2.4: 0.50 0.01 0.06 0.03 0.16 0.27 0.24
-2.2: 0.56 0.01 0.07 0.03 0.18 0.28 0.28
-2.0: 0.63 0.02 0.07 0.03 0.21 0.30 0.33
-1.8: 0.76 0.02 0.07 0.03 0.27 0.38 0.38
-1.6: 0.71 0.02 0.07 0.03 0.25 0.35 0.36
-1.4: 0.70 0.02 0.07 0.03 0.25 0.38 0.32
-1.2: 0.67 0.01 0.06 0.04 0.25 0.36 0.31
-1.0: 0.59 0.01 0.05 0.03 0.22 0.37 0.22
-0.8: 0.52 0.01 0.03 0.03 0.20 0.28 0.23
-0.6: 0.38 0.00 0.02 0.02 0.15 0.22 0.16
-0.4: 0.31 0.00 0.03 0.02 0.12 0.22 0.09
-0.2: 0.23 0.00 0.02 0.01 0.09 0.17 0.05
0.0: 0.04 0.00 0.00 0.00 0.02 0.04 0.00
0.2: 0.09 0.00 0.00 0.01 0.03 0.03 0.06
0.4: 0.31 0.00 0.01 0.02 0.12 0.14 0.18
0.6: 0.42 0.00 0.01 0.03 0.16 0.21 0.21
0.8: 0.41 0.00 0.01 0.03 0.16 0.22 0.19
1.0: 0.27 0.00 0.01 0.02 0.10 0.15 0.12
1.2: 0.23 0.00 0.01 0.03 0.08 0.09 0.15
1.4: 0.50 0.00 0.04 0.06 0.15 0.20 0.30
1.6: 0.60 0.00 0.06 0.08 0.17 0.25 0.35
1.8: 0.66 0.00 0.09 0.08 0.18 0.27 0.39
2.0: 0.81 0.01 0.18 0.09 0.18 0.31 0.49
2.2: 0.96 0.01 0.32 0.09 0.18 0.32 0.64
2.4: 1.00 0.01 0.40 0.09 0.16 0.27 0.72
2.6: 1.05 0.01 0.43 0.09 0.18 0.29 0.76
2.8: 0.93 0.01 0.32 0.09 0.19 0.28 0.64
3.0: 0.70 0.00 0.23 0.07 0.14 0.18 0.51
3.2: 0.65 0.01 0.21 0.07 0.12 0.19 0.45
3.4: 0.63 0.01 0.23 0.06 0.11 0.19 0.44
3.6: 0.40 0.01 0.14 0.04 0.07 0.12 0.28
3.8: 0.29 0.01 0.05 0.04 0.06 0.10 0.19
4.0: 0.25 0.00 0.02 0.02 0.04 0.13 0.12
4.2: 0.23 0.01 0.01 0.01 0.03 0.15 0.07
4.4: 0.29 0.01 0.01 0.01 0.03 0.18 0.10

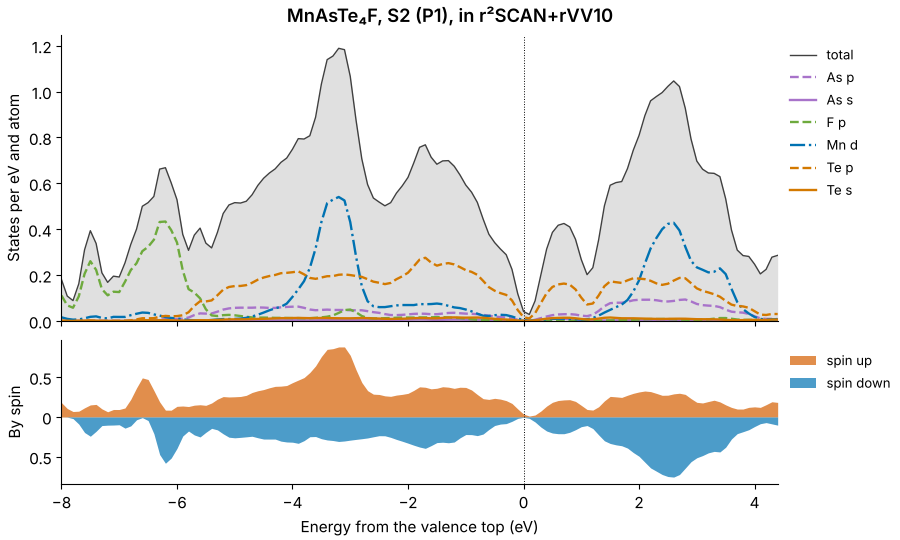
Density of states of S2, smeared by 0.1 eV. The gap on the k-mesh is 0.21 eV. The valence top has most weight on Te p, and the conduction bottom on Te p. No bands along a path were calculated for this cell of 42 atoms.

S20, an ordered state of polymorph S10, has 28 atoms in the cell that was calculated.
Its relaxation, from the learned potential's structure, with the volume in Å³/atom, the pressure in GPa, the largest force in eV/Å and the energy in meV/atom above the last step's:
25.942 +0.94 0.224 +3.12
26.464 +0.29 0.239 +2.79
26.329 +0.04 0.097 +0.67
26.049 +0.09 0.082 +1.26
26.193 +0.04 0.027 0.00
Relaxed:
P21/c; a 9.973, b 4.114, c 19.637, α 90.0, β 114.4, γ 90.0
Mn 4e 0.150 0.690 0.276
Te 4e 0.581 0.768 0.188
Te 4e 0.630 0.734 0.003
Te 4e 0.133 0.751 0.128
Te 4e 0.148 0.726 0.426
As 4e 0.354 0.221 0.164
F 4e 0.083 0.191 0.270
Mn has 6 Te/F at 2.12–3.02 Å; As has 5 Te at 2.70–3.09 Å; Te–Te contacts of 2.89–2.94 Å.
By those neighbours, the Mn polyhedra share corners and edges with one another and form chains; the As polyhedra share edges with one another and form chains. All the bonds between cations and anions together form isolated groups and sheets.

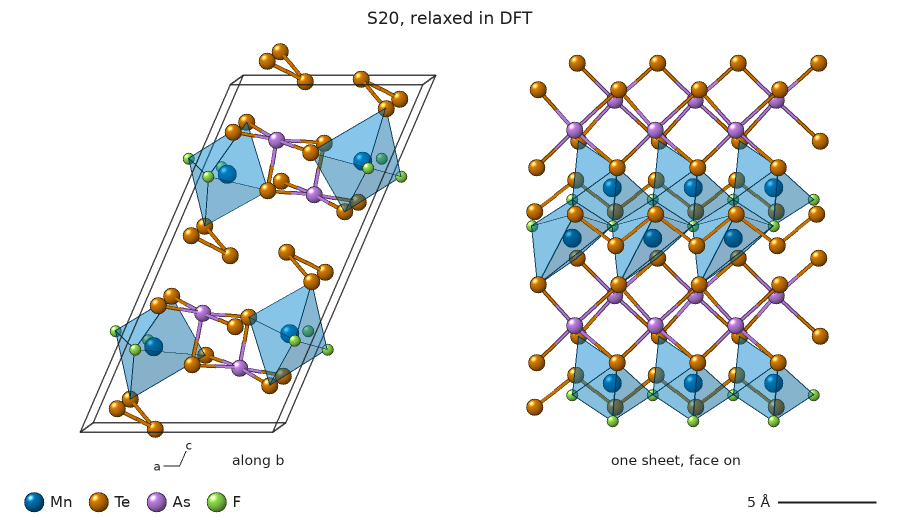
S20, relaxed in DFT, seen along b (left) and as one sheet, face on (right), with its conventional cell outlined. Polyhedra are drawn round Mn.

Volume 26.19 Å³/atom. Energy +18.5 meV/atom above DFT's lowest, where the learned potential had +18.9 above its own lowest of these.
On the final k-mesh, 8×4×2, the largest force is 0.035 eV/Å.
It is a metal, with 0.143 states per eV and atom at the Fermi level (0.084 up and 0.060 down), whose weight in the atoms' spheres is 67% Te p, 12% As p, 8% Mn d, 5% Te s and 3% Te d.
The net moment's size is 19.83 μB for the 28 atoms, with F 0.10 and Mn 4.34 in the atoms' spheres.
The relaxation and the bands in r²SCAN+rVV10 took 92.95 CPU core-hours.
The bands nearest the Fermi level, in eV from it, for the up spin:
Γ: -0.46 -0.38 -0.11 -0.05 0.22 0.47 0.56 0.99
Z: -0.88 -0.51 -0.51 0.34 0.34 0.77 0.77 1.19
D: -0.74 -0.61 -0.61 0.40 0.40 0.69 0.69 1.30
B: -0.51 -0.10 -0.10 0.15 0.15 0.52 0.52 1.16
A: -0.55 -0.05 -0.05 0.07 0.07 0.43 0.43 1.01
E: -0.63 -0.62 -0.62 0.42 0.42 0.54 0.54 1.45
C_2: -1.01 -0.37 -0.37 0.28 0.28 0.70 0.70 1.29
Y_2: -0.56 -0.44 -0.03 0.07 0.25 0.30 0.78 0.78
0.5 of the way from Γ to Z: -0.68 -0.54 -0.23 0.44 0.46 0.73 0.76 1.19
0.5 of the way from Z to D: -0.85 -0.54 -0.54 0.36 0.36 0.74 0.74 1.22
0.5 of the way from D to B: -0.77 -0.19 -0.19 0.46 0.46 0.76 0.76 1.32
0.5 of the way from B to Γ: -0.35 -0.20 -0.16 0.01 0.23 0.48 0.54 1.05
0.5 of the way from Γ to A: -0.39 -0.23 -0.10 0.03 0.17 0.47 0.56 0.84
0.5 of the way from A to E: -0.65 -0.24 -0.24 0.40 0.40 0.71 0.71 1.32
0.5 of the way from E to Z: -0.82 -0.55 -0.55 0.40 0.40 0.69 0.69 1.20
0.5 of the way from Z to C_2: -0.89 -0.48 -0.48 0.31 0.31 0.74 0.74 1.17
0.5 of the way from C_2 to Y_2: -0.68 -0.60 0.11 0.29 0.59 0.61 0.77 1.21
0.5 of the way from Y_2 to Γ: -0.35 -0.14 -0.08 -0.04 0.17 0.40 0.60 0.86
The bands nearest the Fermi level, in eV from it, for the down spin:
Γ: -0.70 -0.48 -0.13 -0.11 0.02 0.32 0.57 0.91
Z: -1.43 -0.86 -0.86 0.16 0.16 0.74 0.74 1.12
D: -1.36 -1.12 -1.12 0.34 0.34 0.57 0.57 1.18
B: -0.71 -0.34 -0.34 0.02 0.02 0.34 0.34 1.09
A: -0.95 -0.22 -0.22 0.08 0.08 0.40 0.40 0.94
E: -1.25 -1.19 -1.19 0.37 0.37 0.45 0.45 1.31
C_2: -1.17 -1.07 -1.07 0.23 0.23 0.60 0.60 1.21
Y_2: -0.91 -0.58 0.00 0.04 0.05 0.24 0.76 0.77
0.5 of the way from Γ to Z: -0.98 -0.79 -0.68 0.42 0.44 0.60 0.63 1.19
0.5 of the way from Z to D: -1.43 -0.97 -0.97 0.23 0.23 0.67 0.67 1.15
0.5 of the way from D to B: -0.99 -0.61 -0.61 0.40 0.40 0.74 0.74 1.20
0.5 of the way from B to Γ: -0.69 -0.45 -0.19 -0.09 0.06 0.28 0.50 0.96
0.5 of the way from Γ to A: -0.62 -0.40 -0.33 0.02 0.08 0.41 0.51 0.89
0.5 of the way from A to E: -0.95 -0.75 -0.75 0.34 0.34 0.65 0.65 1.23
0.5 of the way from E to Z: -1.26 -1.10 -1.10 0.29 0.29 0.60 0.60 1.09
0.5 of the way from Z to C_2: -1.16 -1.00 -1.00 0.22 0.22 0.61 0.61 1.11
0.5 of the way from C_2 to Y_2: -0.97 -0.84 -0.64 0.31 0.50 0.56 0.67 1.18
0.5 of the way from Y_2 to Γ: -0.62 -0.38 -0.23 -0.08 0.12 0.33 0.51 0.83
The density of states per eV and atom, smeared by 0.1 eV, against the energy in eV from the Fermi level. An orbital's share counts only what lies in the atoms' spheres. Energies with no states are left out. Columns: total, F p, Mn d, As p, Te p, Te d, up, down.
-8.0: 0.21 0.13 0.02 0.00 0.00 0.00 0.21 0.00
-7.8: 0.08 0.05 0.01 0.00 0.00 0.00 0.06 0.01
-7.6: 0.32 0.21 0.02 0.00 0.00 0.00 0.13 0.19
-7.4: 0.36 0.23 0.02 0.00 0.00 0.00 0.16 0.20
-7.2: 0.09 0.06 0.00 0.00 0.00 0.00 0.01 0.08
-7.0: 0.15 0.10 0.01 0.00 0.00 0.00 0.02 0.13
-6.8: 0.32 0.20 0.03 0.00 0.01 0.00 0.22 0.10
-6.6: 0.47 0.27 0.04 0.00 0.02 0.00 0.46 0.00
-6.4: 0.46 0.27 0.03 0.00 0.02 0.00 0.33 0.13
-6.2: 0.56 0.32 0.02 0.01 0.03 0.00 0.15 0.41
-6.0: 0.57 0.33 0.02 0.01 0.04 0.00 0.15 0.41
-5.8: 0.45 0.23 0.01 0.01 0.05 0.00 0.20 0.26
-5.6: 0.49 0.18 0.01 0.02 0.08 0.00 0.19 0.30
-5.4: 0.56 0.11 0.01 0.04 0.13 0.00 0.27 0.29
-5.2: 0.55 0.06 0.01 0.05 0.15 0.00 0.25 0.30
-5.0: 0.41 0.02 0.01 0.05 0.12 0.00 0.20 0.21
-4.8: 0.46 0.02 0.02 0.05 0.14 0.00 0.26 0.20
-4.6: 0.64 0.02 0.03 0.06 0.19 0.00 0.36 0.28
-4.4: 0.65 0.02 0.05 0.06 0.19 0.00 0.36 0.29
-4.2: 0.67 0.01 0.09 0.06 0.19 0.00 0.42 0.25
-4.0: 0.80 0.01 0.12 0.07 0.22 0.00 0.47 0.32
-3.8: 0.81 0.01 0.16 0.07 0.21 0.00 0.49 0.32
-3.6: 1.03 0.02 0.38 0.06 0.20 0.00 0.70 0.33
-3.4: 1.03 0.02 0.45 0.05 0.18 0.00 0.74 0.29
-3.2: 1.10 0.03 0.48 0.05 0.19 0.00 0.81 0.29
-3.0: 0.96 0.04 0.36 0.05 0.19 0.00 0.67 0.29
-2.8: 0.73 0.03 0.19 0.05 0.17 0.00 0.47 0.26
-2.6: 0.63 0.02 0.10 0.05 0.18 0.00 0.37 0.26
-2.4: 0.67 0.02 0.08 0.04 0.21 0.00 0.37 0.30
-2.2: 0.57 0.02 0.08 0.03 0.18 0.00 0.31 0.26
-2.0: 0.59 0.02 0.07 0.02 0.20 0.00 0.31 0.28
-1.8: 0.70 0.03 0.08 0.02 0.24 0.00 0.37 0.32
-1.6: 0.69 0.03 0.08 0.02 0.25 0.00 0.34 0.35
-1.4: 0.60 0.01 0.04 0.02 0.23 0.00 0.29 0.31
-1.2: 0.70 0.01 0.04 0.02 0.29 0.01 0.33 0.36
-1.0: 0.60 0.01 0.03 0.01 0.25 0.00 0.32 0.29
-0.8: 0.52 0.01 0.04 0.01 0.22 0.00 0.33 0.19
-0.6: 0.42 0.01 0.04 0.01 0.17 0.00 0.29 0.13
-0.4: 0.21 0.00 0.02 0.01 0.09 0.00 0.16 0.05
-0.2: 0.13 0.00 0.01 0.00 0.05 0.00 0.11 0.02
0.0: 0.12 0.00 0.01 0.01 0.05 0.00 0.07 0.04
0.2: 0.28 0.00 0.01 0.03 0.10 0.01 0.11 0.17
0.4: 0.43 0.00 0.01 0.04 0.16 0.01 0.22 0.21
0.6: 0.41 0.00 0.01 0.04 0.15 0.01 0.20 0.21
0.8: 0.27 0.00 0.01 0.02 0.10 0.01 0.17 0.10
1.0: 0.20 0.00 0.01 0.03 0.06 0.01 0.09 0.11
1.2: 0.57 0.00 0.02 0.08 0.17 0.02 0.24 0.33
1.4: 0.60 0.00 0.03 0.09 0.18 0.02 0.30 0.30
1.6: 0.43 0.00 0.04 0.07 0.12 0.01 0.21 0.22
1.8: 0.61 0.00 0.13 0.09 0.12 0.01 0.19 0.42
2.0: 0.81 0.00 0.24 0.10 0.14 0.02 0.23 0.57
2.2: 0.92 0.01 0.33 0.09 0.15 0.02 0.27 0.65
2.4: 0.93 0.01 0.39 0.08 0.15 0.02 0.26 0.67
2.6: 0.94 0.01 0.39 0.07 0.17 0.02 0.28 0.67
2.8: 0.86 0.01 0.31 0.08 0.17 0.02 0.27 0.59
3.0: 0.68 0.01 0.23 0.07 0.14 0.01 0.18 0.50
3.2: 0.66 0.01 0.21 0.08 0.14 0.01 0.19 0.47
3.4: 0.60 0.01 0.21 0.06 0.11 0.01 0.16 0.44
3.6: 0.30 0.01 0.13 0.03 0.05 0.00 0.05 0.26
3.8: 0.25 0.01 0.06 0.03 0.05 0.01 0.07 0.18
4.0: 0.16 0.00 0.02 0.01 0.02 0.01 0.10 0.07
4.2: 0.21 0.00 0.01 0.01 0.02 0.02 0.15 0.06
4.4: 0.36 0.00 0.01 0.01 0.04 0.03 0.25 0.11
4.6: 0.41 0.01 0.01 0.02 0.04 0.04 0.27 0.14
4.8: 0.46 0.01 0.02 0.02 0.05 0.04 0.26 0.20
5.0: 0.43 0.01 0.02 0.01 0.04 0.04 0.21 0.21
5.2: 0.45 0.00 0.02 0.01 0.04 0.05 0.21 0.24

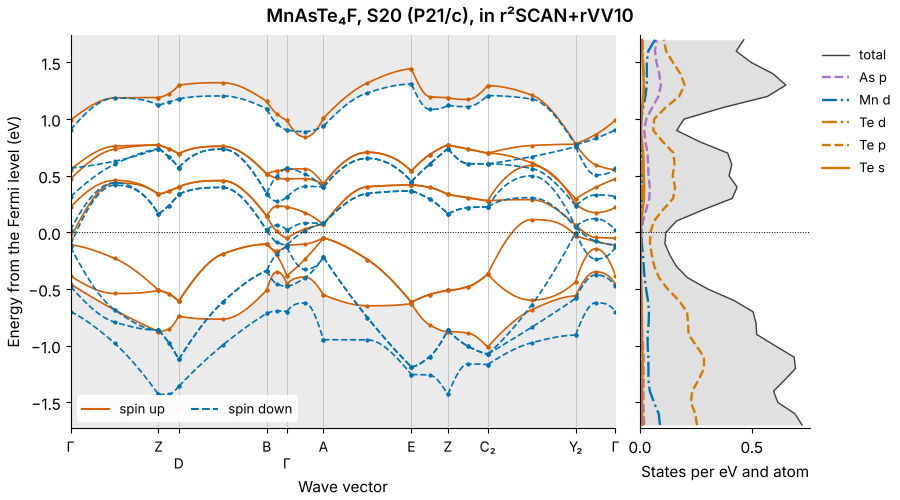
Bands and density of states of S20, in its cell of 28 atoms. It is a metal. Dots are calculated levels and lines join them in order of energy; only 8 bands round the Fermi level were kept for each spin, and any others lie in the grey areas.

S22, an ordered state of polymorph S26, has 14 atoms in the cell that was calculated.
Relaxed:
P1; a 4.201, b 7.885, c 11.966, α 86.7, β 87.6, γ 75.0
Mn 0.467 0.947 0.064
Mn 0.132 0.609 0.055
Te 0.559 0.990 0.314
Te 0.788 0.314 0.585
Te 0.089 0.682 0.818
Te 0.796 0.371 0.813
Te 0.498 0.970 0.832
Te 0.061 0.276 0.099
Te 0.290 0.544 0.321
Te 0.528 0.864 0.534
As 0.029 0.269 0.322
As 0.242 0.587 0.539
F 0.585 0.672 0.072
F 0.989 0.873 0.084
Mn has 6 Te/F at 2.05–3.25 Å; As has 3 Te at 2.64–2.76 Å; Te–Te contacts of 2.76–3.02 Å.
By those neighbours, the Mn polyhedra share corners and edges with one another and form sheets; the As polyhedra share corners with one another and form isolated groups. All the bonds between cations and anions together form isolated groups and sheets.
Volume 27.30 Å³/atom. Energy +21.9 meV/atom above DFT's lowest, where the learned potential had +19.1 above its own lowest of these.
On the final k-mesh, 6×3×2, the largest force is 0.065 eV/Å.
The gap is 0.31 eV, and the smallest direct one 0.39 eV.
The valence top lies at Y in the up spin, and is, by the weights at the k-mesh's own edge, 78% Te p, 10% As p, 4% As s and 3% Te s. Its inverse masses along x, y and z are 4.19, 3.81 and 0.76 per electron mass.
The conduction bottom lies at k = (0.167, 0.000, 0.000) in the calculated cell's axes in the down spin, and is, by the weights at the k-mesh's own edge, 47% Te p, 22% As p, 14% Mn d, 9% Te s and 4% Te d. Its inverse masses along x, y and z are 0.96, 0.87 and 5.65 per electron mass.
The net moment's size is 10.00 μB for the 14 atoms, with F 0.09 and Mn 4.33 to 4.35 in the atoms' spheres.
The relaxation and the bands in r²SCAN+rVV10 took 25 CPU core-hours.

S26, an ordered state, has 14 atoms in the cell that was calculated.
Relaxed:
P1; a 4.200, b 7.986, c 11.899, α 94.1, β 92.6, γ 105.0
Mn 0.618 0.044 0.078
Mn 0.276 0.374 0.056
Te 0.487 0.008 0.322
Te 0.952 0.701 0.586
Te 0.237 0.299 0.823
Te 0.962 0.711 0.822
Te 0.543 0.015 0.835
Te 0.670 0.709 0.100
Te 0.215 0.458 0.326
Te 0.677 0.159 0.539
As 0.741 0.730 0.325
As 0.243 0.428 0.547
F 0.763 0.313 0.081
F 0.160 0.113 0.088
Mn has 6 Te/F at 2.08–3.27 Å; As has 3 or 4 Te at 2.65–3.15 Å (uncounted ones from 3.19); Te–Te contacts of 2.76–2.95 Å.
By those neighbours, the Mn polyhedra share corners and edges with one another and form sheets; the As polyhedra share corners with one another and form chains. All the bonds between cations and anions together form isolated groups and sheets.
Volume 27.40 Å³/atom. Energy +20.8 meV/atom above DFT's lowest, where the learned potential had +19.7 above its own lowest of these.
On the final k-mesh, 6×3×2, the largest force is 0.010 eV/Å.
The gap is 0.39 eV, and the smallest direct one 0.51 eV.
The valence top lies at 0.75 of the way from Γ to T in the up spin, and is, by the weights at the k-mesh's own edge, 77% Te p, 10% As p, 4% As s and 3% Mn d. Its inverse masses along x, y and z are 2.16, 0.67 and 2.24 per electron mass.
The conduction bottom lies at 0.25 of the way from Γ to X in the down spin, and is, by the weights at the k-mesh's own edge, 55% Te p, 20% As p, 10% Mn d, 8% Te s and 4% Te d. Its inverse masses along x, y and z are 0.45, 0.53 and 6.37 per electron mass.
The net moment's size is 10.00 μB for the 14 atoms, with F 0.09 and Mn 4.34 in the atoms' spheres.
The relaxation and the bands in r²SCAN+rVV10 took 62.74 CPU core-hours.

S3, an ordered state of polymorph S4, has 14 atoms in the cell that was calculated.
Its relaxation, from the learned potential's structure, with the volume in Å³/atom, the pressure in GPa, the largest force in eV/Å and the energy in meV/atom above the last step's:
25.856 +1.00 0.228 +4.26
26.376 +0.27 0.231 +3.17
26.391 -0.05 0.089 +1.28
26.373 +0.05 0.070 +0.85
26.408 +0.08 0.057 +0.52
26.536 +0.20 0.096 +0.40
26.516 -0.01 0.032 +0.10
26.552 +0.09 0.053 +0.13
26.518 +0.02 0.014 0.00
Relaxed:
P1; a 4.154, b 9.184, c 9.739, α 88.0, β 89.2, γ 89.5
Mn 0.505 0.659 0.619
Mn 0.004 0.942 0.649
Te 0.453 0.352 0.540
Te 0.020 0.971 0.348
Te 0.025 0.362 0.131
Te 0.523 0.599 0.904
Te 0.001 0.820 0.948
Te 0.510 0.069 0.972
Te 0.977 0.237 0.732
Te 0.477 0.715 0.319
As 0.013 0.509 0.353
As 0.482 0.163 0.228
F 0.003 0.710 0.613
F 0.504 0.894 0.647
Mn has 6 Te/F at 2.12–3.09 Å; As has 4 or 5 Te at 2.59–3.05 Å; Te–Te contacts of 2.88–3.15 Å.
By those neighbours, the Mn polyhedra share corners and edges with one another and form chains; the As polyhedra share corners and edges with one another and form chains. All the bonds between cations and anions together form sheets.

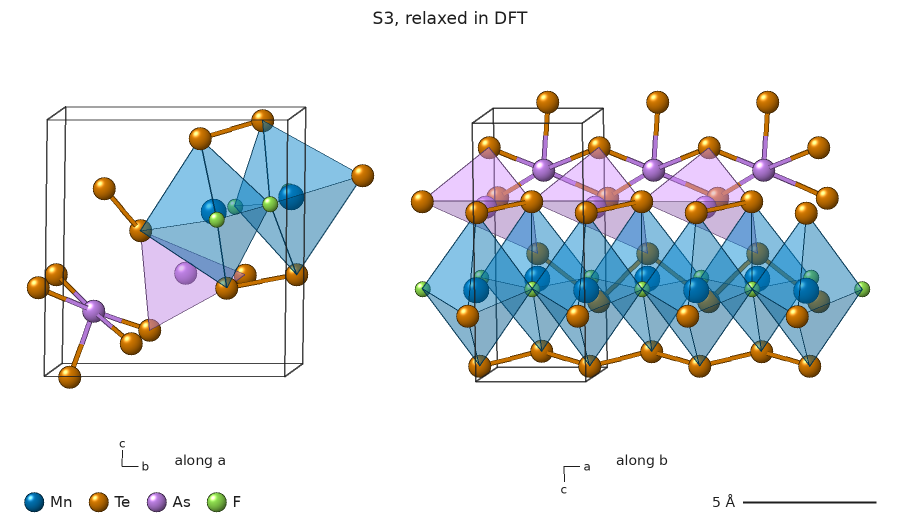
S3, relaxed in DFT, seen along a (left) and along b (right), with its conventional cell outlined. Polyhedra are drawn round Mn and As where four to nine neighbours enclose it.

Volume 26.52 Å³/atom. Energy +5.0 meV/atom above DFT's lowest, where the learned potential had +5.4 above its own lowest of these.
On the final k-mesh, 8×4×4, the largest force is 0.021 eV/Å.
The gap is 0.19 eV, and the smallest direct one 0.35 eV.
The valence top lies at X in the up spin, and is, by the weights at the k-mesh's own edge, 67% Te p, 17% Mn d and 8% As p. Its inverse masses along x, y and z are 7.21, 6.78 and 0.71 per electron mass.
The conduction bottom lies at Γ in the down spin, and is, by the weights at the k-mesh's own edge, 74% Te p, 10% As p and 5% Te s. Its inverse masses along x, y and z are 6.57, 1.91 and 1.19 per electron mass.
The net moment's size is 10.00 μB for the 14 atoms, with F 0.09 and Mn 4.36 to 4.38 in the atoms' spheres.
The relaxation and the bands in r²SCAN+rVV10 took 42.83 CPU core-hours.
The bands nearest the valence top, in eV from it, for the up spin:
Γ: -1.05 -0.82 -0.54 -0.49 0.25 0.42 1.40 1.65
X: -0.96 -0.61 -0.23 0.00 0.35 0.54 1.05 1.07
Y: -1.37 -1.34 -1.02 -0.83 0.63 0.78 1.25 1.72
Z: -1.02 -0.69 -0.59 -0.10 0.39 0.66 1.34 1.43
R: -0.85 -0.62 -0.39 -0.22 0.59 0.66 1.39 1.86
T: -1.39 -1.24 -0.57 -0.32 0.31 0.58 1.94 2.06
U: -0.82 -0.73 -0.62 -0.33 0.33 0.63 0.93 1.08
V: -1.26 -1.14 -0.93 -0.44 0.82 0.92 1.39 1.60
0.25 of the way from Γ to X: -1.07 -0.86 -0.65 -0.32 0.30 0.46 1.36 1.53
0.5 of the way from Γ to X: -1.06 -0.96 -0.49 -0.20 0.41 0.54 1.19 1.31
0.75 of the way from Γ to X: -1.03 -0.76 -0.24 -0.14 0.41 0.59 1.04 1.14
0.25 of the way from Y to Γ: -1.28 -1.07 -0.98 -0.69 0.70 0.83 1.50 1.78
0.5 of the way from Y to Γ: -1.03 -0.84 -0.76 -0.26 0.83 0.99 1.24 1.73
0.75 of the way from Y to Γ: -1.05 -0.59 -0.32 -0.14 0.52 0.78 1.30 1.43
0.25 of the way from Γ to Z: -1.06 -0.85 -0.58 -0.41 0.28 0.45 1.40 1.63
0.5 of the way from Γ to Z: -1.02 -0.86 -0.61 -0.28 0.34 0.53 1.38 1.58
0.75 of the way from Γ to Z: -1.01 -0.73 -0.62 -0.15 0.38 0.62 1.36 1.48
0.25 of the way from R to Γ: -1.20 -0.88 -0.62 -0.20 0.75 0.89 1.62 1.87
0.5 of the way from R to Γ: -1.07 -0.86 -0.68 -0.12 0.64 0.89 1.59 1.82
0.75 of the way from R to Γ: -1.04 -0.57 -0.45 -0.09 0.49 0.71 1.22 1.44
0.25 of the way from Γ to T: -1.03 -0.63 -0.34 -0.15 0.48 0.77 1.25 1.49
0.5 of the way from Γ to T: -0.89 -0.74 -0.56 -0.26 0.56 1.04 1.42 1.76
0.75 of the way from Γ to T: -1.14 -1.06 -0.81 -0.33 0.50 0.85 1.65 1.93
0.25 of the way from U to Γ: -0.93 -0.78 -0.56 -0.34 0.34 0.61 1.02 1.14
0.5 of the way from U to Γ: -1.03 -0.88 -0.55 -0.32 0.33 0.56 1.22 1.34
0.75 of the way from U to Γ: -1.06 -0.91 -0.55 -0.40 0.29 0.47 1.37 1.54
0.25 of the way from Γ to V: -1.05 -0.60 -0.47 -0.13 0.51 0.78 1.18 1.45
0.5 of the way from Γ to V: -1.15 -0.91 -0.48 -0.29 0.68 0.87 1.59 1.79
0.75 of the way from Γ to V: -1.17 -0.99 -0.86 -0.44 0.79 0.92 1.54 1.72
The bands nearest the valence top, in eV from it, for the down spin:
Γ: -1.26 -1.10 -0.67 -0.60 0.19 0.30 1.23 1.54
X: -1.07 -0.91 -0.59 -0.22 0.22 0.45 0.96 1.06
Y: -1.64 -1.61 -1.25 -1.22 0.59 0.74 1.18 1.63
Z: -1.16 -1.00 -0.85 -0.68 0.36 0.59 1.25 1.39
R: -1.91 -1.79 -0.59 -0.27 0.52 0.64 1.34 1.45
T: -1.69 -1.68 -1.36 -1.25 0.26 0.55 1.57 1.63
U: -1.04 -0.87 -0.65 -0.57 0.29 0.58 0.86 0.98
V: -1.60 -1.46 -1.11 -0.78 0.78 0.84 1.19 1.47
0.25 of the way from Γ to X: -1.25 -1.11 -0.77 -0.53 0.24 0.36 1.20 1.42
0.5 of the way from Γ to X: -1.20 -1.09 -0.84 -0.41 0.30 0.48 1.10 1.19
0.75 of the way from Γ to X: -1.13 -0.97 -0.70 -0.29 0.28 0.52 0.96 1.09
0.25 of the way from Y to Γ: -1.58 -1.37 -1.35 -0.97 0.64 0.77 1.39 1.63
0.5 of the way from Y to Γ: -1.33 -0.98 -0.84 -0.73 0.79 0.93 1.13 1.56
0.75 of the way from Y to Γ: -1.31 -1.04 -0.41 -0.22 0.42 0.60 1.19 1.39
0.25 of the way from Γ to Z: -1.23 -1.10 -0.69 -0.63 0.21 0.34 1.24 1.52
0.5 of the way from Γ to Z: -1.17 -1.08 -0.78 -0.66 0.28 0.44 1.27 1.46
0.75 of the way from Γ to Z: -1.16 -1.03 -0.84 -0.67 0.34 0.55 1.26 1.42
0.25 of the way from R to Γ: -1.76 -1.51 -1.10 -0.48 0.63 0.83 1.42 1.60
0.5 of the way from R to Γ: -1.40 -1.13 -0.94 -0.65 0.59 0.82 1.46 1.61
0.75 of the way from R to Γ: -1.27 -1.00 -0.52 -0.30 0.41 0.56 1.14 1.39
0.25 of the way from Γ to T: -1.29 -1.01 -0.41 -0.32 0.39 0.61 1.14 1.45
0.5 of the way from Γ to T: -1.43 -1.18 -0.61 -0.57 0.52 0.92 1.25 1.59
0.75 of the way from Γ to T: -1.58 -1.47 -1.31 -1.06 0.40 0.79 1.44 1.66
0.25 of the way from U to Γ: -1.04 -0.94 -0.67 -0.58 0.30 0.53 0.94 1.04
0.5 of the way from U to Γ: -1.12 -1.02 -0.77 -0.53 0.28 0.43 1.08 1.19
0.75 of the way from U to Γ: -1.24 -1.07 -0.75 -0.55 0.23 0.34 1.21 1.40
0.25 of the way from Γ to V: -1.26 -0.99 -0.54 -0.32 0.41 0.61 1.10 1.38
0.5 of the way from Γ to V: -1.39 -1.17 -0.93 -0.37 0.54 0.82 1.46 1.63
0.75 of the way from Γ to V: -1.51 -1.35 -0.95 -0.69 0.67 0.90 1.37 1.61
The density of states per eV and atom, smeared by 0.1 eV, against the energy in eV from the valence top. An orbital's share counts only what lies in the atoms' spheres. Energies with no states are left out. Columns: total, F p, Mn d, As p, Te p, up, down.
-8.0: 0.14 0.09 0.01 0.00 0.00 0.14 0.00
-7.8: 0.15 0.09 0.01 0.00 0.00 0.12 0.02
-7.6: 0.26 0.17 0.01 0.00 0.00 0.06 0.20
-7.4: 0.35 0.23 0.02 0.00 0.00 0.17 0.18
-7.2: 0.16 0.10 0.01 0.00 0.00 0.07 0.09
-7.0: 0.26 0.17 0.02 0.00 0.00 0.14 0.12
-6.8: 0.25 0.16 0.02 0.00 0.00 0.15 0.10
-6.6: 0.56 0.35 0.04 0.00 0.01 0.55 0.01
-6.4: 0.54 0.35 0.03 0.00 0.01 0.31 0.23
-6.2: 0.69 0.45 0.02 0.01 0.02 0.10 0.59
-6.0: 0.49 0.32 0.01 0.01 0.02 0.12 0.37
-5.8: 0.34 0.14 0.00 0.02 0.05 0.15 0.19
-5.6: 0.35 0.09 0.00 0.02 0.07 0.12 0.22
-5.4: 0.37 0.02 0.01 0.04 0.11 0.21 0.16
-5.2: 0.49 0.03 0.01 0.05 0.14 0.25 0.24
-5.0: 0.47 0.02 0.01 0.05 0.14 0.23 0.23
-4.8: 0.51 0.02 0.01 0.05 0.15 0.27 0.23
-4.6: 0.61 0.02 0.03 0.06 0.19 0.34 0.27
-4.4: 0.63 0.01 0.05 0.06 0.19 0.37 0.27
-4.2: 0.71 0.01 0.06 0.06 0.21 0.39 0.32
-4.0: 0.75 0.01 0.11 0.06 0.21 0.43 0.31
-3.8: 0.80 0.01 0.18 0.06 0.20 0.52 0.27
-3.6: 0.93 0.01 0.31 0.05 0.20 0.63 0.30
-3.4: 1.13 0.02 0.51 0.05 0.19 0.85 0.28
-3.2: 1.15 0.03 0.54 0.05 0.19 0.88 0.28
-3.0: 1.09 0.05 0.42 0.05 0.21 0.78 0.31
-2.8: 0.72 0.02 0.15 0.05 0.20 0.43 0.29
-2.6: 0.48 0.01 0.06 0.04 0.15 0.26 0.22
-2.4: 0.49 0.01 0.06 0.03 0.16 0.26 0.23
-2.2: 0.59 0.02 0.07 0.03 0.19 0.30 0.29
-2.0: 0.63 0.02 0.07 0.03 0.21 0.30 0.32
-1.8: 0.71 0.01 0.07 0.03 0.25 0.34 0.37
-1.6: 0.72 0.02 0.07 0.03 0.26 0.36 0.36
-1.4: 0.75 0.02 0.08 0.03 0.27 0.41 0.34
-1.2: 0.65 0.01 0.06 0.03 0.24 0.37 0.28
-1.0: 0.59 0.01 0.04 0.03 0.22 0.35 0.25
-0.8: 0.49 0.01 0.03 0.03 0.19 0.29 0.20
-0.6: 0.41 0.00 0.02 0.03 0.16 0.24 0.17
-0.4: 0.32 0.00 0.03 0.02 0.12 0.21 0.11
-0.2: 0.20 0.00 0.02 0.01 0.08 0.17 0.04
0.0: 0.04 0.00 0.00 0.00 0.02 0.04 0.00
0.2: 0.08 0.00 0.00 0.00 0.03 0.02 0.06
0.4: 0.33 0.00 0.01 0.02 0.13 0.14 0.18
0.6: 0.45 0.00 0.01 0.03 0.17 0.22 0.23
0.8: 0.39 0.00 0.01 0.03 0.15 0.22 0.18
1.0: 0.25 0.00 0.01 0.02 0.10 0.13 0.12
1.2: 0.26 0.00 0.01 0.03 0.09 0.10 0.15
1.4: 0.49 0.00 0.04 0.06 0.15 0.19 0.29
1.6: 0.60 0.00 0.06 0.08 0.17 0.26 0.34
1.8: 0.67 0.00 0.09 0.09 0.18 0.29 0.38
2.0: 0.78 0.01 0.19 0.09 0.17 0.28 0.50
2.2: 0.93 0.01 0.32 0.09 0.16 0.29 0.64
2.4: 1.01 0.01 0.40 0.09 0.16 0.28 0.73
2.6: 1.09 0.01 0.42 0.10 0.19 0.34 0.74
2.8: 0.92 0.01 0.32 0.09 0.19 0.27 0.65
3.0: 0.69 0.00 0.24 0.07 0.14 0.17 0.52
3.2: 0.65 0.01 0.21 0.07 0.12 0.21 0.44
3.4: 0.62 0.01 0.23 0.06 0.10 0.18 0.44
3.6: 0.41 0.01 0.14 0.04 0.08 0.13 0.28
3.8: 0.26 0.00 0.05 0.03 0.06 0.10 0.17
4.0: 0.25 0.00 0.02 0.02 0.05 0.13 0.13

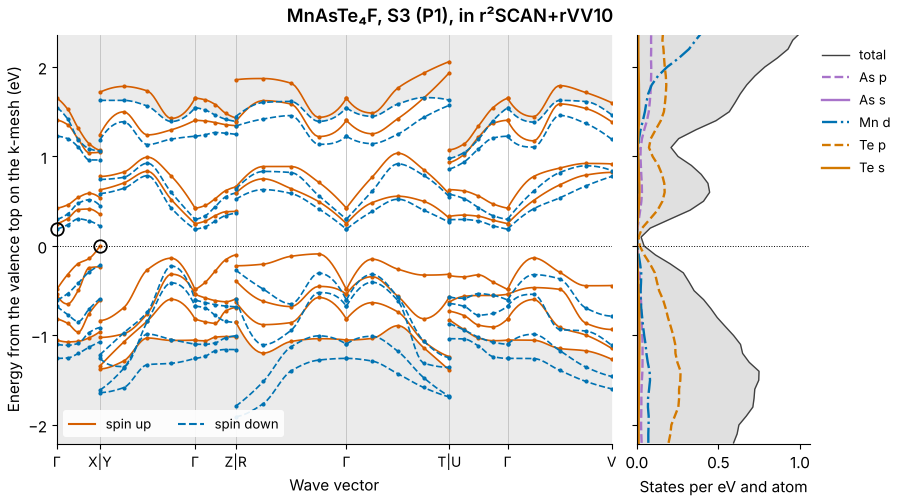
Bands and density of states of S3, in its cell of 14 atoms. The gap is 0.19 eV and indirect. The valence top lies at X with most weight on Te p, and the conduction bottom at Γ with most on Te p. Dots are calculated levels and lines join them in order of energy; only 8 bands round the valence top were kept for each spin, and any others lie in the grey areas. Rings mark the band edges.

S32, an ordered state, has 42 atoms in the cell that was calculated.
Relaxed:
P1; a 4.070, b 13.651, c 21.128, α 101.9, β 90.0, γ 90.0
Mn 0.550 0.228 0.313
Mn 0.050 0.392 0.263
Mn 0.548 0.008 0.612
Mn 0.048 0.059 0.491
Mn 0.549 0.627 0.012
Mn 0.049 0.761 0.935
Te 0.548 0.094 0.394
Te 0.048 0.257 0.131
Te 0.550 0.886 0.336
Te 0.549 0.391 0.444
Te 0.049 0.506 0.395
Te 0.548 0.267 0.631
Te 0.050 0.269 0.528
Te 0.550 0.079 0.189
Te 0.051 0.771 0.676
Te 0.049 0.840 0.447
Te 0.051 0.551 0.615
Te 0.543 0.090 0.747
Te 0.052 0.260 0.737
Te 0.547 0.071 0.966
Te 0.049 0.953 0.782
Te 0.549 0.803 0.540
Te 0.549 0.511 0.108
Te 0.050 0.615 0.820
Te 0.047 0.188 0.901
Te 0.549 0.811 0.117
Te 0.048 0.950 0.015
Te 0.549 0.642 0.317
Te 0.049 0.574 0.217
Te 0.548 0.449 0.908
As 0.050 0.007 0.251
As 0.049 0.823 0.203
As 0.550 0.714 0.758
As 0.551 0.537 0.700
As 0.049 0.371 0.967
As 0.547 0.311 0.063
F 0.050 0.259 0.303
F 0.550 0.356 0.266
F 0.048 0.028 0.595
F 0.548 0.044 0.523
F 0.049 0.657 0.001
F 0.549 0.732 0.949
Mn has 5 to 7 Te/F at 2.03–3.18 Å; As has 2 to 4 Te at 2.60–3.26 Å; As–As contacts of 2.48–2.51 Å; Te–Te contacts of 2.85–3.15 Å.
By those neighbours, the Mn polyhedra share corners and edges with one another and form chains; the As polyhedra share corners and edges with one another and form chains. All the bonds between cations and anions together form isolated groups and chains.
Volume 27.35 Å³/atom. Energy +21.1 meV/atom above DFT's lowest, where the learned potential had +20.1 above its own lowest of these.
On the final k-mesh, 8×3×2, the largest force is 0.055 eV/Å.
It is a metal, with 0.103 states per eV and atom at the Fermi level (0.065 up and 0.037 down), whose weight in the atoms' spheres is 65% Te p, 13% As p, 10% Mn d and 5% Te s.
The net moment's size is 29.70 μB for the 42 atoms, with F 0.09 and Mn 4.31 to 4.37 in the atoms' spheres.
The relaxation and the bands in r²SCAN+rVV10 took 167.53 CPU core-hours.

S33, an ordered state of polymorph S10, has 28 atoms in the cell that was calculated.
Relaxed:
P1; a 4.146, b 9.735, c 18.274, α 84.6, β 89.6, γ 89.8
Mn 0.777 0.293 0.676
Mn 0.269 0.261 0.824
Mn 0.786 0.761 0.162
Mn 0.288 0.743 0.311
Te 0.651 0.201 0.958
Te 0.233 0.569 0.811
Te 0.688 0.582 0.671
Te 0.228 0.964 0.558
Te 0.743 0.994 0.671
Te 0.181 0.355 0.537
Te 0.172 0.971 0.810
Te 0.718 0.618 0.918
Te 0.678 0.681 0.449
Te 0.255 0.042 0.313
Te 0.687 0.053 0.176
Te 0.231 0.408 0.074
Te 0.760 0.447 0.186
Te 0.128 0.811 0.025
Te 0.202 0.453 0.315
Te 0.730 0.069 0.427
As 0.238 0.627 0.562
As 0.724 0.910 0.917
As 0.246 0.128 0.071
As 0.743 0.410 0.428
F 0.273 0.276 0.707
F 0.769 0.281 0.792
F 0.289 0.743 0.194
F 0.787 0.757 0.278
Mn has 6 Te/F at 2.11–3.06 Å; As has 4 to 6 Te at 2.70–3.28 Å (uncounted ones from 3.26); Te–Te contacts of 2.88–3.15 Å.
By those neighbours, the Mn polyhedra share corners and edges with one another and form chains; the As polyhedra share corners and edges with one another and form chains. All the bonds between cations and anions together form isolated groups and sheets.
Volume 26.23 Å³/atom. Energy +19.6 meV/atom above DFT's lowest, where the learned potential had +20.2 above its own lowest of these.
On the final k-mesh, 6×3×2, the largest force is 0.024 eV/Å.
The gap is 0.18 eV, and the smallest direct one 0.34 eV.
The valence top lies at 0.5 of the way from U to Γ in the up spin, and is, by the weights at the k-mesh's own edge, 68% Te p, 15% Mn d, 5% As p and 4% As s. Its inverse masses along x, y and z are 1.01, 3.43 and 1.20 per electron mass.
The conduction bottom lies at Z in the down spin, and is, by the weights at the k-mesh's own edge, 71% Te p, 9% As p, 6% Te s, 5% Mn d and 4% Te d. Its inverse masses along x, y and z are 7.28, 0.39 and 4.05 per electron mass.
The net moment's size is 20.00 μB for the 28 atoms, with F 0.09 and Mn 4.35 in the atoms' spheres.
The relaxation and the bands in r²SCAN+rVV10 took 11423 s on 60 CPU cores (Intel(R) Xeon(R) Processor), not counting earlier runs of it.

S38, an ordered state, has 28 atoms in the cell that was calculated.
Relaxed:
P1; a 4.045, b 9.780, c 18.943, α 80.3, β 89.7, γ 89.5
Mn 0.473 0.243 0.174
Mn 0.980 0.390 0.835
Mn 0.484 0.408 0.689
Mn 0.968 0.223 0.325
Te 0.972 0.385 0.985
Te 0.978 0.696 0.805
Te 0.475 0.552 0.178
Te 0.983 0.654 0.064
Te 0.478 0.931 0.219
Te 0.980 0.938 0.089
Te 0.980 0.086 0.863
Te 0.463 0.696 0.927
Te 0.462 0.171 0.450
Te 0.945 0.449 0.555
Te 0.469 0.697 0.688
Te 0.481 0.523 0.431
Te 0.457 0.128 0.673
Te 0.967 0.828 0.558
Te 0.976 0.929 0.330
Te 0.963 0.518 0.314
As 0.475 0.214 0.034
As 0.479 0.011 0.958
As 0.953 0.168 0.570
As 0.467 0.898 0.462
F 0.972 0.244 0.194
F 0.480 0.382 0.810
F 0.982 0.388 0.725
F 0.470 0.238 0.284
Mn has 5 to 7 Te/F at 2.06–3.32 Å (uncounted ones from 2.45); As has 2 to 5 Te at 2.64–3.23 Å (uncounted ones from 3.18); As–As contacts of 2.64 Å; Te–Te contacts of 2.89–3.19 Å.
By those neighbours, the Mn polyhedra share corners and edges with one another and form chains; the As polyhedra share corners and edges with one another and form chains. All the bonds between cations and anions together form isolated groups and chains.
Volume 26.38 Å³/atom. Energy +21.2 meV/atom above DFT's lowest, where the learned potential had +21.2 above its own lowest of these.
On the final k-mesh, 8×4×2, the largest force is 0.055 eV/Å.
It is a metal, with 0.207 states per eV and atom at the Fermi level (0.114 up and 0.093 down), whose weight in the atoms' spheres is 69% Te p, 8% Mn d, 8% As p, 6% Te s and 3% Te d.
The net moment's size is 19.58 μB for the 28 atoms, with F 0.09 to 0.10, Mn 4.31 to 4.35 and Te -0.06 to 0.04 in the atoms' spheres.
The relaxation and the bands in r²SCAN+rVV10 took 103.05 CPU core-hours.

S4, an ordered state, has 14 atoms in the cell that was calculated.
Its relaxation, from the learned potential's structure, with the volume in Å³/atom, the pressure in GPa, the largest force in eV/Å and the energy in meV/atom above the last step's:
25.830 +1.00 0.227 +3.32
26.350 +0.24 0.215 +1.93
26.370 +0.02 0.069 +0.28
26.348 +0.04 0.041 +0.08
26.327 +0.09 0.017 +0.03
26.360 +0.06 0.007 0.00
Relaxed:
Pm; a 9.205, b 4.136, c 9.701, α 90.0, β 92.3, γ 90.0
Mn 1b 0.343 0.500 0.618
Mn 1a 0.059 0.000 0.644
Te 1b 0.651 0.500 0.545
Te 1a 0.026 0.000 0.346
Te 1a 0.636 0.000 0.129
Te 1b 0.399 0.500 0.906
Te 1a 0.179 0.000 0.947
Te 1b 0.928 0.500 0.972
Te 1a 0.765 0.000 0.736
Te 1b 0.288 0.500 0.317
As 1a 0.489 0.000 0.351
As 1b 0.835 0.500 0.230
F 1a 0.292 0.000 0.613
F 1b 0.108 0.500 0.646
Mn has 6 Te/F at 2.12–3.10 Å; As has 3 or 5 Te at 2.58–2.91 Å; Te–Te contacts of 2.93–3.12 Å.
By those neighbours, the Mn polyhedra share corners and edges with one another and form chains; the As polyhedra share corners and edges with one another and form chains. All the bonds between cations and anions together form sheets.

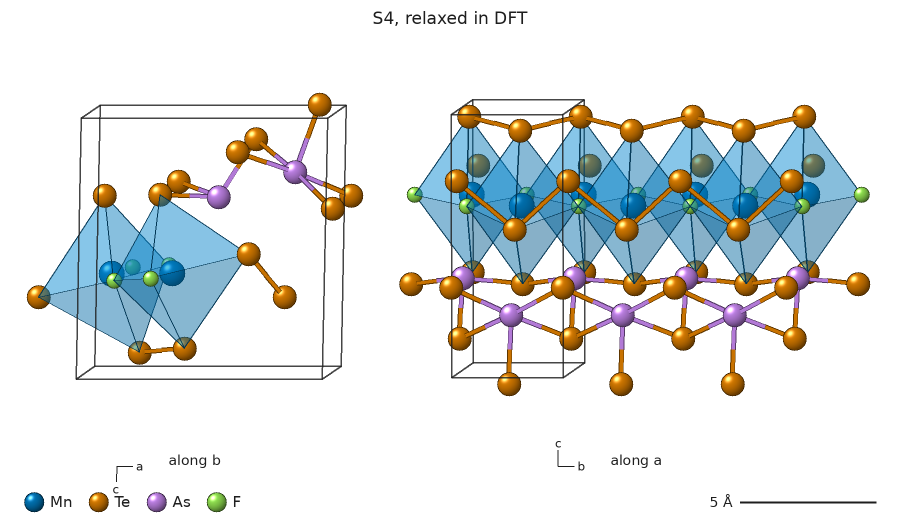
S4, relaxed in DFT, seen along b (left) and along a (right), with its conventional cell outlined. Polyhedra are drawn round Mn.

Volume 26.36 Å³/atom. Energy +5.8 meV/atom above DFT's lowest, where the learned potential had +5.5 above its own lowest of these.
On the final k-mesh, 8×4×4, the largest force is 0.022 eV/Å.
It is a metal, with 0.109 states per eV and atom at the Fermi level (0.057 up and 0.051 down), whose weight in the atoms' spheres is 69% Te p, 10% As p, 8% Mn d and 5% Te s.
The net moment's size is 9.98 μB for the 14 atoms, with F 0.09 and Mn 4.36 to 4.38 in the atoms' spheres.
The relaxation and the bands in r²SCAN+rVV10 took 21.43 CPU core-hours.
The bands nearest the Fermi level, in eV from it, for the up spin:
Γ: -1.14 -0.86 -0.69 -0.55 0.11 0.26 1.39 1.61
Z: -1.50 -1.46 -1.07 -0.96 0.54 0.71 1.13 1.56
D: -1.52 -1.39 -0.62 -0.38 0.19 0.46 1.92 1.95
B: -1.10 -0.73 -0.64 -0.17 0.34 0.36 1.27 1.35
A: -0.80 -0.78 -0.54 -0.49 0.09 0.50 0.80 0.94
E: -0.88 -0.56 -0.48 -0.30 0.39 0.58 1.31 1.80
C_2: -1.37 -1.32 -0.96 -0.49 0.73 0.89 1.26 1.48
Y_2: -1.03 -0.65 -0.23 0.08 0.19 0.21 0.95 0.97
0.25 of the way from Γ to Z: -1.17 -0.62 -0.39 -0.13 0.40 0.55 1.29 1.35
0.5 of the way from Γ to Z: -1.10 -0.98 -0.78 -0.33 0.77 0.88 1.14 1.62
0.75 of the way from Γ to Z: -1.38 -1.21 -1.07 -0.81 0.59 0.75 1.44 1.63
0.25 of the way from Z to D: -1.45 -1.39 -1.03 -0.88 0.50 0.65 1.26 1.54
0.5 of the way from Z to D: -1.43 -1.35 -0.87 -0.69 0.40 0.55 1.53 1.63
0.75 of the way from Z to D: -1.47 -1.37 -0.70 -0.48 0.26 0.48 1.80 1.81
0.25 of the way from D to B: -1.27 -1.17 -0.90 -0.35 0.37 0.79 1.63 1.88
0.5 of the way from D to B: -0.93 -0.63 -0.39 -0.33 0.28 0.90 1.61 1.67
0.75 of the way from D to B: -0.90 -0.75 -0.65 -0.17 0.45 0.58 1.16 1.32
0.25 of the way from B to Γ: -1.10 -0.76 -0.70 -0.22 0.30 0.37 1.29 1.40
0.5 of the way from B to Γ: -1.14 -0.91 -0.70 -0.35 0.21 0.34 1.34 1.50
0.75 of the way from B to Γ: -1.16 -0.90 -0.71 -0.48 0.14 0.28 1.38 1.58
0.25 of the way from Γ to A: -1.15 -0.99 -0.69 -0.47 0.12 0.33 1.36 1.49
0.5 of the way from Γ to A: -1.15 -0.96 -0.65 -0.41 0.14 0.43 1.19 1.22
0.75 of the way from Γ to A: -0.93 -0.84 -0.58 -0.46 0.13 0.49 0.91 1.02
0.25 of the way from A to E: -1.12 -1.06 -0.85 -0.45 0.40 0.60 1.23 1.57
0.5 of the way from A to E: -1.22 -0.93 -0.75 -0.28 0.32 0.81 1.65 1.88
0.75 of the way from A to E: -1.16 -1.05 -0.55 -0.26 0.69 0.83 1.48 1.73
0.25 of the way from E to Z: -1.00 -0.69 -0.56 -0.46 0.40 0.63 1.47 1.82
0.5 of the way from E to Z: -1.24 -1.05 -0.79 -0.69 0.42 0.70 1.56 1.56
0.75 of the way from E to Z: -1.46 -1.40 -0.98 -0.87 0.49 0.73 1.24 1.48
0.25 of the way from Z to C_2: -1.41 -1.36 -1.05 -0.96 0.54 0.69 1.23 1.55
0.5 of the way from Z to C_2: -1.27 -1.26 -1.06 -0.84 0.56 0.75 1.37 1.55
0.75 of the way from Z to C_2: -1.30 -1.28 -1.01 -0.60 0.65 0.86 1.41 1.44
0.25 of the way from C_2 to Y_2: -1.21 -1.00 -0.82 -0.51 0.66 0.75 1.48 1.76
0.5 of the way from C_2 to Y_2: -1.21 -0.96 -0.83 -0.50 0.70 0.87 1.26 1.89
0.75 of the way from C_2 to Y_2: -1.20 -1.01 -0.71 -0.38 0.20 0.56 1.31 1.62
0.25 of the way from Y_2 to Γ: -1.11 -0.83 -0.28 -0.14 0.30 0.35 0.95 1.03
0.5 of the way from Y_2 to Γ: -1.13 -1.12 -0.59 -0.24 0.31 0.36 1.12 1.21
0.75 of the way from Y_2 to Γ: -1.18 -0.92 -0.79 -0.39 0.17 0.29 1.34 1.45
The bands nearest the Fermi level, in eV from it, for the down spin:
Γ: -1.32 -1.20 -0.76 -0.68 0.07 0.13 1.19 1.50
Z: -1.76 -1.71 -1.33 -1.32 0.50 0.68 1.05 1.49
D: -1.80 -1.80 -1.50 -1.38 0.15 0.42 1.49 1.50
B: -1.29 -1.04 -0.94 -0.71 0.28 0.34 1.16 1.30
A: -1.14 -0.84 -0.74 -0.50 0.04 0.45 0.72 0.85
E: -1.97 -1.95 -0.52 -0.37 0.31 0.56 1.28 1.34
C_2: -1.72 -1.62 -1.16 -0.83 0.74 0.75 1.07 1.35
Y_2: -1.17 -0.96 -0.64 -0.07 0.09 0.12 0.92 0.93
0.25 of the way from Γ to Z: -1.41 -1.13 -0.45 -0.18 0.32 0.36 1.19 1.30
0.5 of the way from Γ to Z: -1.41 -1.06 -0.88 -0.82 0.72 0.81 1.04 1.45
0.75 of the way from Γ to Z: -1.68 -1.48 -1.41 -1.06 0.53 0.70 1.32 1.50
0.25 of the way from Z to D: -1.77 -1.71 -1.35 -1.33 0.45 0.60 1.17 1.47
0.5 of the way from Z to D: -1.80 -1.73 -1.42 -1.36 0.32 0.49 1.35 1.48
0.75 of the way from Z to D: -1.80 -1.78 -1.47 -1.37 0.19 0.44 1.46 1.50
0.25 of the way from D to B: -1.71 -1.53 -1.45 -1.21 0.23 0.72 1.34 1.57
0.5 of the way from D to B: -1.63 -1.39 -0.53 -0.40 0.17 0.81 1.28 1.45
0.75 of the way from D to B: -1.19 -0.94 -0.77 -0.41 0.30 0.49 1.06 1.24
0.25 of the way from B to Γ: -1.28 -1.07 -0.91 -0.72 0.25 0.32 1.17 1.33
0.5 of the way from B to Γ: -1.25 -1.18 -0.83 -0.74 0.17 0.25 1.20 1.40
0.75 of the way from B to Γ: -1.28 -1.22 -0.76 -0.72 0.10 0.17 1.20 1.47
0.25 of the way from Γ to A: -1.29 -1.20 -0.86 -0.60 0.07 0.19 1.15 1.36
0.5 of the way from Γ to A: -1.20 -1.18 -0.88 -0.55 0.09 0.30 1.04 1.08
0.75 of the way from Γ to A: -1.15 -0.97 -0.78 -0.55 0.07 0.40 0.82 0.93
0.25 of the way from A to E: -1.27 -1.12 -1.00 -0.90 0.28 0.57 1.11 1.50
0.5 of the way from A to E: -1.56 -1.19 -1.04 -0.92 0.24 0.79 1.42 1.65
0.75 of the way from A to E: -1.86 -1.70 -0.91 -0.66 0.59 0.79 1.36 1.55
0.25 of the way from E to Z: -1.92 -1.87 -0.68 -0.56 0.29 0.58 1.35 1.40
0.5 of the way from E to Z: -1.83 -1.79 -1.02 -0.94 0.30 0.62 1.28 1.46
0.75 of the way from E to Z: -1.78 -1.75 -1.27 -1.24 0.43 0.67 1.13 1.38
0.25 of the way from Z to C_2: -1.77 -1.69 -1.23 -1.22 0.49 0.67 1.12 1.46
0.5 of the way from Z to C_2: -1.76 -1.68 -1.12 -1.04 0.51 0.70 1.21 1.39
0.75 of the way from Z to C_2: -1.73 -1.67 -1.12 -0.89 0.62 0.75 1.22 1.29
0.25 of the way from C_2 to Y_2: -1.58 -1.50 -0.87 -0.66 0.57 0.69 1.30 1.57
0.5 of the way from C_2 to Y_2: -1.43 -1.32 -0.84 -0.76 0.52 0.84 1.21 1.63
0.75 of the way from C_2 to Y_2: -1.31 -1.23 -0.84 -0.73 0.14 0.46 1.14 1.48
0.25 of the way from Y_2 to Γ: -1.22 -1.00 -0.82 -0.25 0.23 0.23 0.92 0.95
0.5 of the way from Y_2 to Γ: -1.24 -1.14 -1.05 -0.44 0.24 0.28 1.05 1.08
0.75 of the way from Y_2 to Γ: -1.30 -1.24 -0.88 -0.59 0.13 0.19 1.15 1.36
The density of states per eV and atom, smeared by 0.1 eV, against the energy in eV from the Fermi level. An orbital's share counts only what lies in the atoms' spheres. Energies with no states are left out. Columns: total, F p, Mn d, As p, Te p, up, down.
-8.0: 0.13 0.08 0.01 0.00 0.00 0.12 0.00
-7.8: 0.21 0.14 0.01 0.00 0.00 0.08 0.13
-7.6: 0.33 0.22 0.02 0.00 0.00 0.12 0.21
-7.4: 0.25 0.17 0.01 0.00 0.00 0.11 0.13
-7.2: 0.20 0.13 0.02 0.00 0.00 0.14 0.06
-7.0: 0.25 0.17 0.02 0.00 0.00 0.09 0.16
-6.8: 0.39 0.24 0.03 0.00 0.01 0.36 0.02
-6.6: 0.56 0.36 0.04 0.00 0.01 0.49 0.07
-6.4: 0.62 0.41 0.02 0.01 0.02 0.14 0.48
-6.2: 0.60 0.40 0.01 0.01 0.02 0.08 0.52
-6.0: 0.36 0.20 0.01 0.01 0.03 0.15 0.21
-5.8: 0.37 0.12 0.00 0.02 0.07 0.13 0.24
-5.6: 0.31 0.04 0.00 0.02 0.08 0.15 0.16
-5.4: 0.44 0.02 0.01 0.04 0.13 0.24 0.20
-5.2: 0.47 0.02 0.01 0.05 0.14 0.24 0.23
-5.0: 0.48 0.02 0.01 0.05 0.14 0.25 0.23
-4.8: 0.56 0.02 0.02 0.05 0.17 0.31 0.26
-4.6: 0.62 0.01 0.04 0.06 0.19 0.36 0.26
-4.4: 0.68 0.01 0.05 0.06 0.20 0.39 0.30
-4.2: 0.75 0.01 0.08 0.06 0.22 0.41 0.34
-4.0: 0.76 0.01 0.14 0.06 0.20 0.47 0.29
-3.8: 0.84 0.01 0.23 0.05 0.20 0.56 0.28
-3.6: 1.02 0.01 0.41 0.05 0.19 0.72 0.31
-3.4: 1.12 0.02 0.53 0.05 0.18 0.86 0.26
-3.2: 1.16 0.04 0.52 0.05 0.20 0.86 0.30
-3.0: 0.97 0.04 0.31 0.06 0.22 0.66 0.32
-2.8: 0.56 0.01 0.09 0.05 0.16 0.32 0.24
-2.6: 0.45 0.01 0.06 0.04 0.13 0.25 0.20
-2.4: 0.53 0.01 0.06 0.03 0.17 0.28 0.25
-2.2: 0.61 0.02 0.07 0.03 0.20 0.29 0.32
-2.0: 0.64 0.01 0.07 0.02 0.23 0.31 0.34
-1.8: 0.73 0.01 0.07 0.03 0.26 0.35 0.38
-1.6: 0.77 0.02 0.08 0.03 0.27 0.40 0.36
-1.4: 0.67 0.02 0.07 0.03 0.24 0.38 0.29
-1.2: 0.68 0.01 0.05 0.04 0.25 0.39 0.28
-1.0: 0.53 0.01 0.04 0.03 0.20 0.31 0.22
-0.8: 0.43 0.00 0.03 0.03 0.17 0.25 0.17
-0.6: 0.34 0.00 0.02 0.02 0.13 0.21 0.13
-0.4: 0.30 0.00 0.03 0.02 0.12 0.20 0.10
-0.2: 0.15 0.00 0.01 0.01 0.06 0.12 0.03
0.0: 0.07 0.00 0.00 0.00 0.03 0.03 0.03
0.2: 0.24 0.00 0.01 0.02 0.10 0.09 0.15
0.4: 0.41 0.00 0.01 0.03 0.16 0.20 0.21
0.6: 0.39 0.00 0.01 0.03 0.16 0.21 0.18
0.8: 0.33 0.00 0.01 0.02 0.13 0.17 0.16
1.0: 0.18 0.00 0.01 0.02 0.06 0.08 0.10
1.2: 0.33 0.00 0.02 0.04 0.11 0.13 0.20
1.4: 0.57 0.00 0.05 0.07 0.17 0.22 0.35
1.6: 0.63 0.00 0.06 0.08 0.18 0.30 0.33
1.8: 0.73 0.01 0.13 0.09 0.18 0.27 0.46
2.0: 0.87 0.01 0.25 0.09 0.17 0.29 0.58
2.2: 0.95 0.01 0.36 0.09 0.16 0.28 0.67
2.4: 1.07 0.01 0.42 0.10 0.18 0.32 0.75
2.6: 1.03 0.01 0.38 0.10 0.19 0.33 0.70
2.8: 0.76 0.00 0.27 0.08 0.15 0.19 0.57
3.0: 0.68 0.01 0.23 0.07 0.13 0.19 0.49
3.2: 0.64 0.01 0.22 0.07 0.11 0.21 0.44
3.4: 0.54 0.01 0.20 0.05 0.09 0.16 0.38
3.6: 0.33 0.01 0.08 0.04 0.07 0.11 0.22
3.8: 0.28 0.00 0.03 0.03 0.06 0.12 0.16

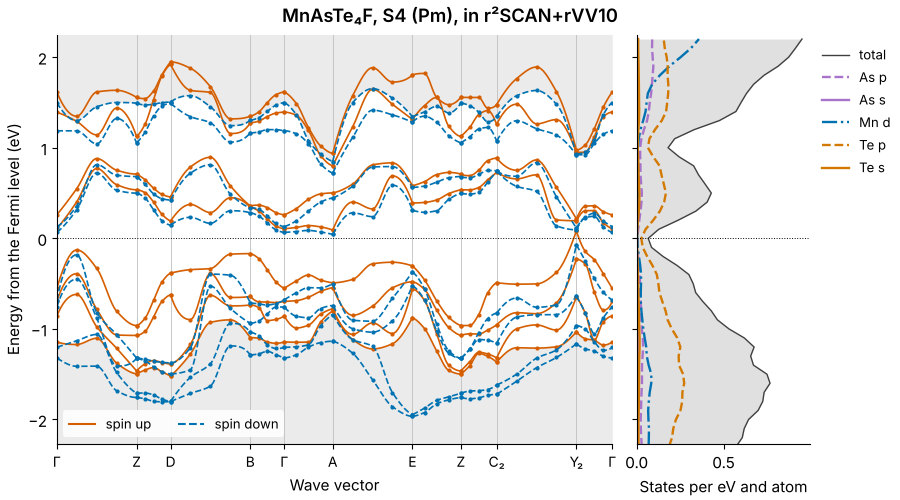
Bands and density of states of S4, in its cell of 14 atoms. It is a metal. Dots are calculated levels and lines join them in order of energy; only 8 bands round the Fermi level were kept for each spin, and any others lie in the grey areas.

S40, an ordered state, has 28 atoms in the cell that was calculated.
Relaxed:
P1; a 4.128, b 9.729, c 18.461, α 94.8, β 91.8, γ 90.3
Mn 0.276 0.699 0.677
Mn 0.802 0.747 0.824
Mn 0.148 0.249 0.166
Mn 0.667 0.255 0.313
Te 0.164 0.805 0.962
Te 0.781 0.447 0.823
Te 0.291 0.410 0.671
Te 0.722 0.016 0.549
Te 0.259 0.991 0.659
Te 0.776 0.631 0.538
Te 0.778 0.036 0.814
Te 0.275 0.381 0.926
Te 0.276 0.306 0.449
Te 0.713 0.953 0.307
Te 0.194 0.957 0.176
Te 0.703 0.597 0.082
Te 0.194 0.566 0.195
Te 0.845 0.214 0.025
Te 0.735 0.544 0.318
Te 0.238 0.913 0.420
As 0.741 0.364 0.567
As 0.239 0.084 0.918
As 0.740 0.872 0.070
As 0.237 0.577 0.432
F 0.783 0.717 0.709
F 0.298 0.729 0.792
F 0.649 0.258 0.196
F 0.163 0.247 0.280
Mn has 6 or 7 Te/F at 2.11–3.36 Å; As has 5 Te at 2.68–3.16 Å; Te–Te contacts of 2.85–3.18 Å.
By those neighbours, the Mn polyhedra share corners and edges with one another and form chains; the As polyhedra share corners and edges with one another and form chains. All the bonds between cations and anions together form isolated groups and sheets.
Volume 26.38 Å³/atom. Energy +21.1 meV/atom above DFT's lowest, where the learned potential had +21.3 above its own lowest of these.
On the final k-mesh, 8×4×2, the largest force is 0.042 eV/Å.
It is a metal, with 0.138 states per eV and atom at the Fermi level (0.088 up and 0.050 down), whose weight in the atoms' spheres is 67% Te p, 11% Mn d, 10% As p and 4% Te s.
The net moment's size is 19.73 μB for the 28 atoms, with F 0.09, Mn 4.33 to 4.35 and As 0.03 to 0.05 in the atoms' spheres.
The relaxation and the bands in r²SCAN+rVV10 took 12434 s on 60 CPU cores (Intel(R) Xeon(R) Processor), not counting earlier runs of it.

S49, an ordered state, has 42 atoms in the cell that was calculated.
Relaxed:
P1; a 4.077, b 13.899, c 20.698, α 71.7, β 89.9, γ 89.8
Mn 0.478 0.347 0.684
Mn 0.977 0.439 0.779
Mn 0.475 0.981 0.337
Mn 0.973 0.083 0.432
Mn 0.477 0.645 0.016
Mn 0.977 0.760 0.099
Te 0.974 0.616 0.645
Te 0.977 0.242 0.879
Te 0.979 0.930 0.726
Te 0.487 0.316 0.559
Te 0.479 0.535 0.574
Te 0.470 0.350 0.373
Te 0.482 0.126 0.539
Te 0.479 0.145 0.776
Te 0.474 0.833 0.262
Te 0.980 0.893 0.536
Te 0.979 0.549 0.417
Te 0.474 0.166 0.232
Te 0.972 0.257 0.300
Te 0.477 0.024 0.027
Te 0.974 0.922 0.158
Te 0.477 0.796 0.455
Te 0.471 0.496 0.944
Te 0.977 0.570 0.212
Te 0.976 0.217 0.086
Te 0.479 0.819 0.898
Te 0.977 0.923 0.952
Te 0.477 0.710 0.718
Te 0.972 0.593 0.843
Te 0.472 0.460 0.137
As 0.980 0.127 0.691
As 0.479 0.916 0.632
As 0.978 0.745 0.381
As 0.465 0.549 0.313
As 0.977 0.410 0.062
As 0.476 0.228 0.976
F 0.978 0.359 0.705
F 0.477 0.426 0.759
F 0.974 0.990 0.357
F 0.473 0.065 0.406
F 0.977 0.661 0.035
F 0.477 0.744 0.082
Mn has 6 or 7 Te/F at 2.09–3.23 Å; As has 3 to 6 Te at 2.57–3.03 Å (uncounted ones from 3.10); Te–Te contacts of 2.80–3.17 Å.
By those neighbours, the Mn polyhedra share corners and edges with one another and form chains; the As polyhedra share corners and edges with one another and form chains. All the bonds between cations and anions together form sheets.
Volume 26.51 Å³/atom. Energy +19.7 meV/atom above DFT's lowest, where the learned potential had +22.1 above its own lowest of these.
On the final k-mesh, 8×3×2, the largest force is 0.023 eV/Å.
It is a metal, with 0.203 states per eV and atom at the Fermi level (0.137 up and 0.066 down), whose weight in the atoms' spheres is 70% Te p, 12% Mn d, 6% As p and 4% Te s.
The net moment's size is 28.77 μB for the 42 atoms, with F 0.09 to 0.10, Mn 4.25 to 4.38 and Te -0.07 to 0.03 in the atoms' spheres.
The relaxation and the bands in r²SCAN+rVV10 took 336.72 CPU core-hours.

S5, an ordered state, has 42 atoms in the cell that was calculated.
Its relaxation, from the learned potential's structure, with the volume in Å³/atom, the pressure in GPa, the largest force in eV/Å and the energy in meV/atom above the last step's:
25.929 +0.99 0.361 +10.00
26.417 +0.39 0.365 +8.00
26.786 -0.13 0.237 +3.94
26.728 +0.07 0.110 +2.77
26.774 +0.08 0.051 +2.37
26.807 0.00 0.037 +2.26
26.807 +0.04 0.261 +2.54
26.294 +0.47 0.260 +2.60
26.467 +0.22 0.101 +0.33
26.467 +0.17 0.099 +0.34
26.994 -0.33 0.115 +1.29
26.495 +0.01 0.047 +0.06
26.472 +0.04 0.021 0.00
Relaxed:
P1; a 4.148, b 13.602, c 20.389, α 104.9, β 90.2, γ 90.0
Mn 0.642 0.707 0.681
Mn 0.145 0.592 0.765
Mn 0.652 0.032 0.341
Mn 0.158 0.920 0.429
Mn 0.660 0.375 0.009
Mn 0.157 0.254 0.091
Te 0.581 0.868 0.613
Te 0.158 0.773 0.876
Te 0.170 0.126 0.742
Te 0.646 0.541 0.564
Te 0.146 0.433 0.621
Te 0.679 0.666 0.368
Te 0.130 0.776 0.508
Te 0.605 0.872 0.806
Te 0.602 0.191 0.269
Te 0.166 0.109 0.539
Te 0.168 0.458 0.412
Te 0.675 0.862 0.226
Te 0.160 0.760 0.288
Te 0.672 0.012 0.038
Te 0.125 0.103 0.166
Te 0.618 0.213 0.464
Te 0.661 0.523 0.927
Te 0.160 0.438 0.205
Te 0.168 0.619 0.055
Te 0.674 0.203 0.894
Te 0.151 0.100 0.954
Te 0.647 0.331 0.696
Te 0.166 0.428 0.830
Te 0.672 0.541 0.141
As 0.150 0.929 0.721
As 0.629 0.129 0.645
As 0.158 0.259 0.382
As 0.696 0.467 0.320
As 0.182 0.817 0.088
As 0.687 0.814 0.008
F 0.140 0.690 0.697
F 0.645 0.601 0.746
F 0.151 0.020 0.361
F 0.656 0.937 0.411
F 0.161 0.362 0.028
F 0.656 0.274 0.077
Mn has 6 Te/F at 2.11–3.18 Å; As has 1 to 5 Te at 2.60–3.08 Å (uncounted ones from 3.17, among them F); As–As contacts of 2.61–2.65 Å; Te–Te contacts of 2.87–3.17 Å.
By those neighbours, the Mn polyhedra share corners and edges with one another and form chains; the As polyhedra share corners and edges with one another and form isolated groups and chains. All the bonds between cations and anions together form isolated groups and chains.

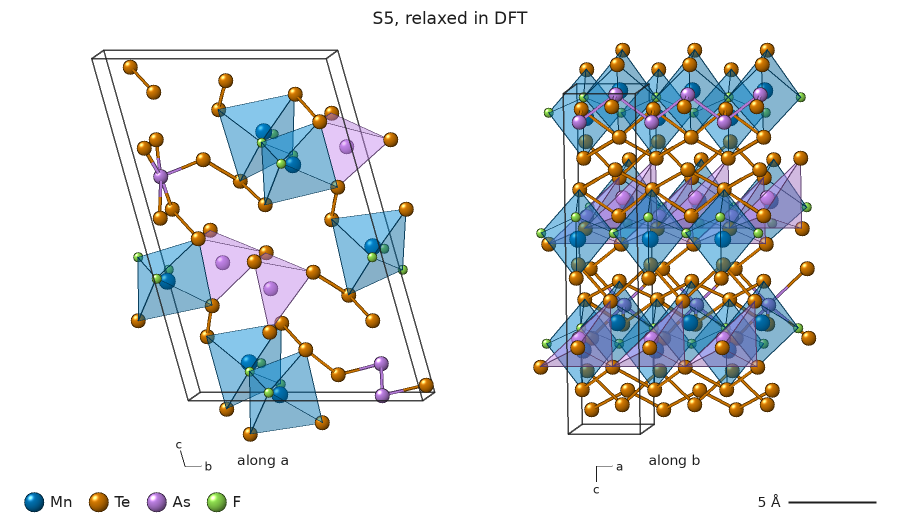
S5, relaxed in DFT, seen along a (left) and along b (right), with its conventional cell outlined. Polyhedra are drawn round Mn and As where four to nine neighbours enclose it.

Volume 26.47 Å³/atom. Energy +9.0 meV/atom above DFT's lowest, where the learned potential had +8.5 above its own lowest of these.
On the final k-mesh, 8×3×2, the largest force is 0.059 eV/Å.
It is a metal, with 0.098 states per eV and atom at the Fermi level (0.056 up and 0.041 down), whose weight in the atoms' spheres is 64% Te p, 16% As p, 7% Mn d and 5% Te s.
The net moment's size is 29.88 μB for the 42 atoms, with F 0.09 and Mn 4.35 to 4.37 in the atoms' spheres.
The relaxation and the bands in r²SCAN+rVV10 took 7132 s on 60 CPU cores (Intel(R) Xeon(R) Processor), not counting earlier runs of it.
The density of states per eV and atom, smeared by 0.1 eV, against the energy in eV from the Fermi level. An orbital's share counts only what lies in the atoms' spheres. Energies with no states are left out. Columns: total, F p, Mn d, As p, Te p, up, down.
-8.0: 0.14 0.09 0.01 0.00 0.00 0.13 0.01
-7.8: 0.19 0.13 0.01 0.00 0.00 0.08 0.11
-7.6: 0.33 0.22 0.02 0.00 0.00 0.11 0.21
-7.4: 0.26 0.17 0.01 0.00 0.00 0.12 0.14
-7.2: 0.19 0.12 0.02 0.00 0.00 0.11 0.08
-7.0: 0.26 0.17 0.02 0.00 0.00 0.12 0.14
-6.8: 0.37 0.24 0.03 0.00 0.01 0.34 0.04
-6.6: 0.56 0.36 0.04 0.00 0.01 0.48 0.08
-6.4: 0.61 0.40 0.02 0.00 0.02 0.18 0.43
-6.2: 0.63 0.41 0.01 0.01 0.02 0.10 0.53
-6.0: 0.38 0.22 0.01 0.01 0.03 0.14 0.24
-5.8: 0.35 0.12 0.00 0.02 0.07 0.13 0.22
-5.6: 0.30 0.05 0.00 0.02 0.08 0.14 0.16
-5.4: 0.42 0.02 0.01 0.04 0.13 0.23 0.19
-5.2: 0.48 0.03 0.01 0.05 0.14 0.25 0.24
-5.0: 0.53 0.02 0.01 0.06 0.16 0.27 0.26
-4.8: 0.56 0.02 0.02 0.06 0.17 0.30 0.26
-4.6: 0.60 0.01 0.03 0.05 0.18 0.33 0.27
-4.4: 0.64 0.01 0.05 0.06 0.19 0.36 0.28
-4.2: 0.70 0.01 0.07 0.06 0.21 0.39 0.31
-4.0: 0.75 0.01 0.14 0.06 0.20 0.46 0.29
-3.8: 0.84 0.01 0.23 0.05 0.20 0.57 0.27
-3.6: 1.01 0.01 0.41 0.05 0.19 0.73 0.28
-3.4: 1.16 0.02 0.53 0.05 0.19 0.86 0.29
-3.2: 1.16 0.04 0.51 0.05 0.20 0.87 0.29
-3.0: 0.93 0.04 0.31 0.05 0.20 0.64 0.29
-2.8: 0.60 0.02 0.10 0.04 0.17 0.33 0.27
-2.6: 0.49 0.01 0.06 0.03 0.16 0.26 0.23
-2.4: 0.57 0.01 0.07 0.03 0.19 0.30 0.27
-2.2: 0.62 0.01 0.07 0.03 0.21 0.31 0.31
-2.0: 0.68 0.01 0.07 0.03 0.23 0.33 0.35
-1.8: 0.71 0.01 0.07 0.03 0.25 0.34 0.37
-1.6: 0.69 0.02 0.08 0.03 0.24 0.36 0.33
-1.4: 0.68 0.02 0.07 0.03 0.24 0.38 0.31
-1.2: 0.63 0.01 0.06 0.04 0.23 0.35 0.28
-1.0: 0.59 0.01 0.04 0.04 0.22 0.35 0.25
-0.8: 0.43 0.00 0.03 0.03 0.16 0.26 0.17
-0.6: 0.34 0.00 0.03 0.03 0.13 0.23 0.12
-0.4: 0.28 0.00 0.02 0.03 0.10 0.19 0.09
-0.2: 0.17 0.00 0.01 0.02 0.06 0.12 0.05
0.0: 0.07 0.00 0.00 0.01 0.03 0.04 0.03
0.2: 0.13 0.00 0.00 0.01 0.05 0.06 0.08
0.4: 0.29 0.00 0.01 0.02 0.11 0.13 0.16
0.6: 0.39 0.00 0.01 0.03 0.15 0.19 0.20
0.8: 0.39 0.00 0.01 0.03 0.15 0.20 0.20
1.0: 0.37 0.00 0.01 0.03 0.13 0.18 0.18
1.2: 0.41 0.00 0.02 0.04 0.14 0.17 0.24
1.4: 0.54 0.00 0.04 0.05 0.18 0.23 0.31
1.6: 0.60 0.00 0.07 0.06 0.18 0.25 0.35
1.8: 0.71 0.00 0.12 0.08 0.19 0.27 0.43
2.0: 0.86 0.01 0.23 0.09 0.18 0.32 0.54
2.2: 0.97 0.01 0.36 0.09 0.16 0.30 0.67
2.4: 1.07 0.01 0.43 0.09 0.18 0.31 0.76
2.6: 1.00 0.01 0.41 0.08 0.17 0.25 0.75
2.8: 0.78 0.00 0.27 0.08 0.15 0.22 0.56
3.0: 0.65 0.01 0.21 0.07 0.12 0.20 0.45
3.2: 0.61 0.01 0.21 0.07 0.10 0.19 0.42
3.4: 0.56 0.01 0.20 0.06 0.09 0.16 0.40
3.6: 0.33 0.01 0.09 0.04 0.06 0.12 0.22

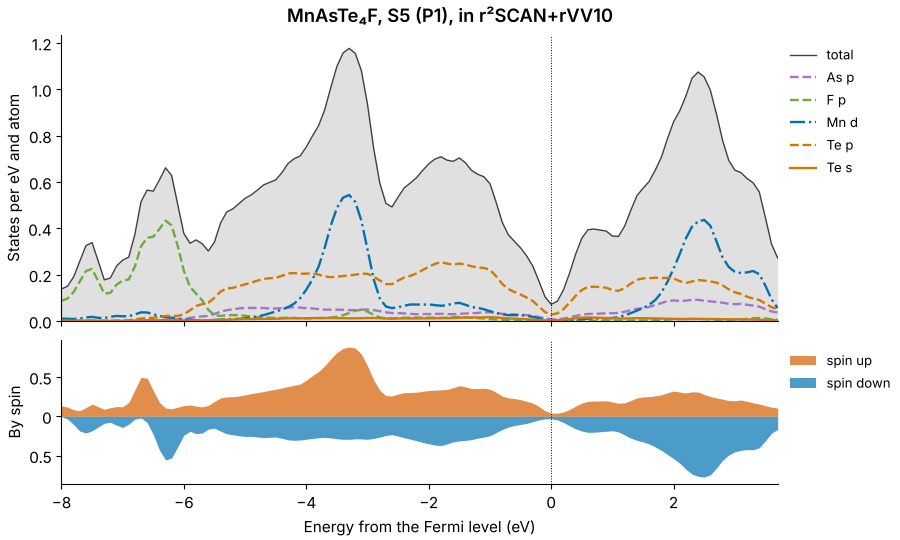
Density of states of S5, smeared by 0.1 eV. It is a metal. No bands along a path were calculated for this cell of 42 atoms.

S6, an ordered state, has 42 atoms in the cell that was calculated.
Its relaxation, from the learned potential's structure, with the volume in Å³/atom, the pressure in GPa, the largest force in eV/Å and the energy in meV/atom above the last step's:
25.915 +0.99 0.365 +9.12
26.436 +0.27 0.364 +7.09
26.519 +0.13 0.150 +3.20
26.577 +0.16 0.085 +2.25
26.657 -0.02 0.045 +2.00
26.636 0.00 0.021 +1.91
26.636 +0.05 0.284 +3.30
26.106 +0.65 0.273 +3.99
26.444 +0.14 0.098 +0.60
26.520 -0.09 0.222 +0.62
26.411 +0.01 0.048 +0.27
26.440 0.00 0.053 +0.22
26.440 +0.01 0.343 +5.90
26.971 -0.60 0.322 +5.95
26.549 +0.04 0.127 +2.14
26.629 +0.17 0.205 +1.66
26.671 0.00 0.142 +1.54
26.668 -0.01 0.043 +1.33
26.645 +0.06 0.026 +1.25
26.645 +0.11 0.266 +2.69
26.130 +0.70 0.265 +3.33
26.458 +0.18 0.149 +0.47
26.516 -0.07 0.151 +0.29
26.466 +0.01 0.023 0.00
Relaxed:
P1; a 4.145, b 13.617, c 20.499, α 106.1, β 90.1, γ 90.1
Mn 0.530 0.709 0.684
Mn 0.027 0.590 0.767
Mn 0.521 0.031 0.351
Mn 0.023 0.922 0.437
Mn 0.535 0.361 0.017
Mn 0.037 0.250 0.104
Te 0.533 0.852 0.601
Te 0.039 0.771 0.878
Te 0.551 0.132 0.688
Te 0.545 0.532 0.569
Te 0.023 0.430 0.627
Te 0.523 0.661 0.374
Te 0.031 0.757 0.502
Te 0.534 0.889 0.803
Te 0.463 0.194 0.286
Te 0.042 0.105 0.547
Te 0.046 0.454 0.416
Te 0.523 0.860 0.235
Te 0.025 0.761 0.295
Te 0.547 0.982 0.037
Te 0.018 0.105 0.180
Te 0.483 0.201 0.477
Te 0.483 0.516 0.943
Te 0.045 0.440 0.214
Te 0.042 0.788 0.080
Te 0.554 0.183 0.900
Te 0.019 0.075 0.965
Te 0.540 0.345 0.712
Te 0.002 0.433 0.839
Te 0.508 0.544 0.136
As 0.029 0.953 0.736
As 0.015 0.141 0.785
As 0.031 0.257 0.393
As 0.503 0.457 0.319
As 0.040 0.591 0.058
As 0.563 0.780 0.976
F 0.031 0.692 0.701
F 0.527 0.607 0.751
F 0.018 0.017 0.368
F 0.523 0.931 0.418
F 0.034 0.344 0.033
F 0.536 0.264 0.084
Mn has 6 Te/F at 2.11–3.17 Å; As has 2 to 5 Te at 2.59–3.18 Å (uncounted ones from 3.16, among them F); As–As contacts of 2.49 Å; Te–Te contacts of 2.79–3.18 Å.
By those neighbours, the Mn polyhedra share corners and edges with one another and form chains; the As polyhedra share corners and edges with one another and form chains. All the bonds between cations and anions together form isolated groups and chains.

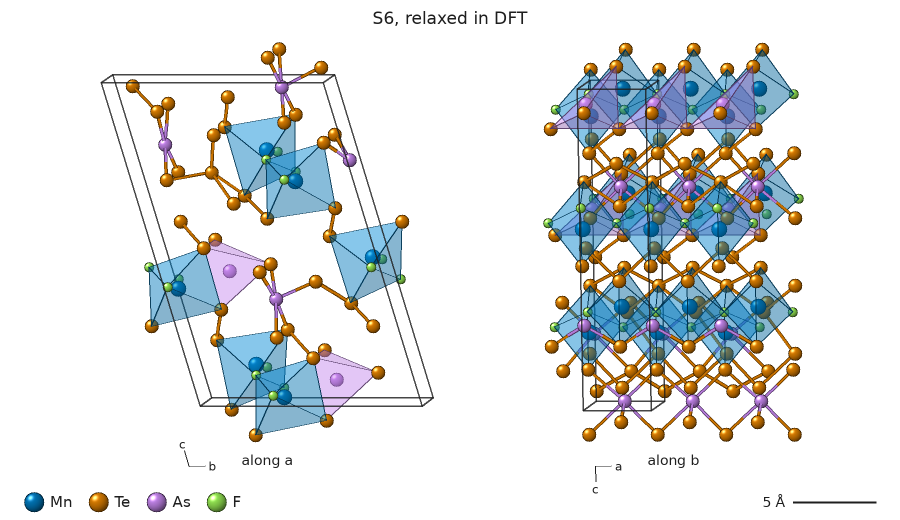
S6, relaxed in DFT, seen along a (left) and along b (right), with its conventional cell outlined. Polyhedra are drawn round Mn and As where four to nine neighbours enclose it.

Volume 26.47 Å³/atom. Energy +12.0 meV/atom above DFT's lowest, where the learned potential had +9.7 above its own lowest of these.
On the final k-mesh, 6×2×2, the largest force is 0.023 eV/Å.
The gap is 0.05 eV, and the smallest direct one 0.24 eV.
The valence top lies at k = (0.000, 0.500, 0.000) in the calculated cell's axes in the up spin, and is, by the weights at the k-mesh's own edge, 67% Te p, 15% Mn d, 8% As p and 4% Te s. Its inverse masses along x, y and z are 5.53, 2.16 and 5.14 per electron mass.
The conduction bottom lies at k = (0.500, 0.500, 0.500) in the calculated cell's axes in the down spin, and is, by the weights at the k-mesh's own edge, 70% Te p, 11% Te s, 8% As p, 4% Te d and 4% Mn d. Its inverse masses along x, y and z are 1.45, 3.08 and 1.86 per electron mass.
The net moment's size is 29.99 μB for the 42 atoms, with F 0.09 and Mn 4.35 to 4.37 in the atoms' spheres.
The relaxation and the bands in r²SCAN+rVV10 took 16105 s on 60 CPU cores (Intel(R) Xeon(R) Processor), not counting earlier runs of it.
The density of states per eV and atom, smeared by 0.1 eV, against the energy in eV from the valence top. An orbital's share counts only what lies in the atoms' spheres. Energies with no states are left out. Columns: total, F p, Mn d, As p, Te p, up, down.
-8.0: 0.14 0.08 0.01 0.00 0.00 0.13 0.00
-7.8: 0.13 0.08 0.01 0.00 0.00 0.07 0.06
-7.6: 0.37 0.24 0.02 0.00 0.00 0.13 0.23
-7.4: 0.26 0.17 0.02 0.00 0.00 0.14 0.13
-7.2: 0.18 0.12 0.01 0.00 0.00 0.08 0.11
-7.0: 0.22 0.15 0.02 0.00 0.00 0.10 0.12
-6.8: 0.35 0.23 0.03 0.00 0.00 0.28 0.07
-6.6: 0.52 0.32 0.04 0.00 0.01 0.50 0.02
-6.4: 0.60 0.39 0.03 0.00 0.02 0.27 0.33
-6.2: 0.65 0.42 0.01 0.01 0.02 0.07 0.57
-6.0: 0.46 0.28 0.01 0.01 0.03 0.14 0.32
-5.8: 0.36 0.13 0.00 0.02 0.06 0.15 0.21
-5.6: 0.35 0.07 0.00 0.03 0.08 0.14 0.21
-5.4: 0.40 0.03 0.01 0.03 0.12 0.23 0.17
-5.2: 0.51 0.03 0.01 0.05 0.15 0.26 0.25
-5.0: 0.50 0.02 0.01 0.05 0.15 0.25 0.25
-4.8: 0.53 0.01 0.02 0.05 0.16 0.29 0.24
-4.6: 0.59 0.01 0.03 0.06 0.18 0.33 0.27
-4.4: 0.60 0.01 0.05 0.05 0.18 0.35 0.26
-4.2: 0.71 0.01 0.07 0.06 0.21 0.40 0.31
-4.0: 0.75 0.01 0.12 0.06 0.21 0.45 0.30
-3.8: 0.82 0.01 0.20 0.05 0.20 0.53 0.28
-3.6: 1.00 0.01 0.39 0.05 0.20 0.71 0.29
-3.4: 1.15 0.02 0.52 0.05 0.20 0.84 0.30
-3.2: 1.18 0.04 0.54 0.05 0.20 0.90 0.29
-3.0: 0.95 0.04 0.35 0.05 0.19 0.68 0.27
-2.8: 0.65 0.02 0.12 0.05 0.18 0.39 0.26
-2.6: 0.52 0.01 0.06 0.04 0.16 0.27 0.24
-2.4: 0.53 0.01 0.06 0.03 0.17 0.27 0.26
-2.2: 0.59 0.01 0.07 0.03 0.19 0.30 0.29
-2.0: 0.63 0.02 0.07 0.03 0.21 0.30 0.33
-1.8: 0.70 0.01 0.07 0.03 0.24 0.34 0.35
-1.6: 0.73 0.02 0.08 0.03 0.26 0.37 0.36
-1.4: 0.72 0.02 0.07 0.04 0.26 0.39 0.33
-1.2: 0.64 0.01 0.05 0.04 0.24 0.34 0.30
-1.0: 0.58 0.01 0.05 0.04 0.21 0.34 0.23
-0.8: 0.44 0.00 0.03 0.03 0.17 0.27 0.18
-0.6: 0.37 0.00 0.03 0.03 0.14 0.23 0.14
-0.4: 0.30 0.00 0.02 0.02 0.11 0.20 0.10
-0.2: 0.20 0.00 0.01 0.01 0.08 0.14 0.05
0.0: 0.07 0.00 0.00 0.00 0.03 0.04 0.02
0.2: 0.15 0.00 0.00 0.01 0.06 0.06 0.09
0.4: 0.30 0.00 0.01 0.02 0.12 0.14 0.16
0.6: 0.39 0.00 0.01 0.03 0.14 0.18 0.21
0.8: 0.43 0.00 0.01 0.03 0.16 0.22 0.21
1.0: 0.36 0.00 0.01 0.03 0.13 0.17 0.19
1.2: 0.39 0.00 0.02 0.04 0.14 0.19 0.20
1.4: 0.46 0.00 0.03 0.05 0.15 0.19 0.27
1.6: 0.59 0.00 0.06 0.07 0.18 0.24 0.35
1.8: 0.69 0.00 0.11 0.08 0.19 0.29 0.41
2.0: 0.82 0.01 0.22 0.09 0.17 0.29 0.53
2.2: 0.93 0.01 0.35 0.09 0.16 0.28 0.65
2.4: 0.98 0.01 0.42 0.08 0.15 0.25 0.73
2.6: 0.97 0.01 0.41 0.08 0.15 0.25 0.72
2.8: 0.87 0.01 0.30 0.09 0.16 0.28 0.59
3.0: 0.70 0.01 0.23 0.08 0.13 0.21 0.49
3.2: 0.65 0.01 0.20 0.08 0.12 0.21 0.44
3.4: 0.58 0.01 0.21 0.06 0.09 0.16 0.42
3.6: 0.37 0.01 0.11 0.04 0.07 0.13 0.25
3.8: 0.31 0.01 0.04 0.04 0.07 0.13 0.18
4.0: 0.25 0.00 0.02 0.02 0.04 0.13 0.12
4.2: 0.26 0.01 0.01 0.01 0.03 0.18 0.08
4.4: 0.27 0.01 0.01 0.01 0.03 0.16 0.11

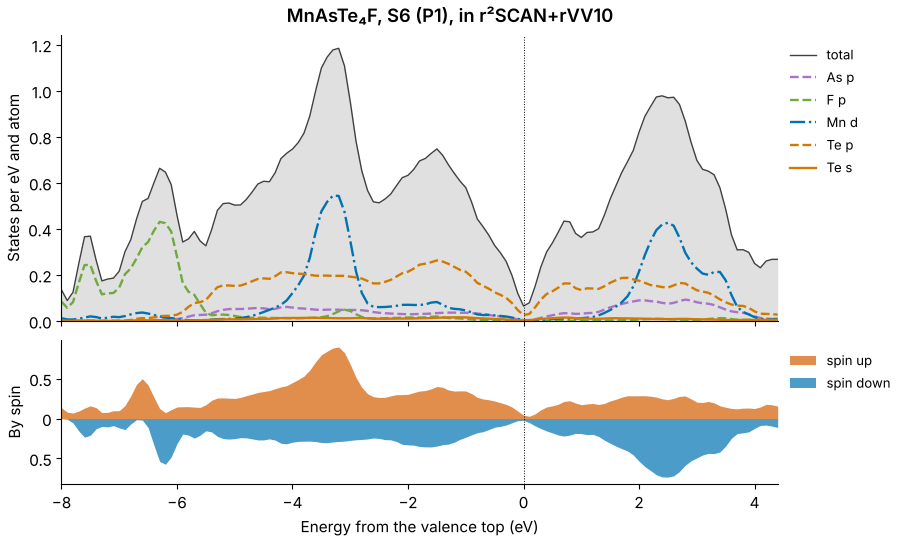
Density of states of S6, smeared by 0.1 eV. The gap on the k-mesh is 0.05 eV. The valence top has most weight on Te p, and the conduction bottom on Te p. No bands along a path were calculated for this cell of 42 atoms.

S7, an ordered state, has 14 atoms in the cell that was calculated.
Its relaxation, from the learned potential's structure, with the volume in Å³/atom, the pressure in GPa, the largest force in eV/Å and the energy in meV/atom above the last step's:
26.977 +0.98 0.234 +3.24
27.519 +0.49 0.220 +2.01
27.616 +0.05 0.030 +0.09
27.652 0.00 0.016 0.00
Relaxed:
P1; a 4.054, b 8.100, c 12.500, α 78.4, β 80.8, γ 75.8
Mn 0.403 0.181 0.070
Mn 0.763 0.530 0.006
Te 0.031 0.707 0.292
Te 0.535 0.528 0.461
Te 0.892 0.486 0.787
Te 0.139 0.908 0.864
Te 0.511 0.204 0.825
Te 0.563 0.817 0.115
Te 0.298 0.153 0.317
Te 0.757 0.989 0.562
As 0.701 0.382 0.286
As 0.294 0.808 0.666
F 0.277 0.462 0.044
F 0.872 0.249 0.065
Mn has 5 or 6 Te/F at 2.09–3.02 Å; As has 3 Te at 2.61–2.70 Å; Te–Te contacts of 2.98–3.07 Å.
By those neighbours, the Mn polyhedra share corners and edges with one another and form sheets; the As polyhedra share corners with one another and form chains. All the bonds between cations and anions together form isolated groups, chains and sheets.

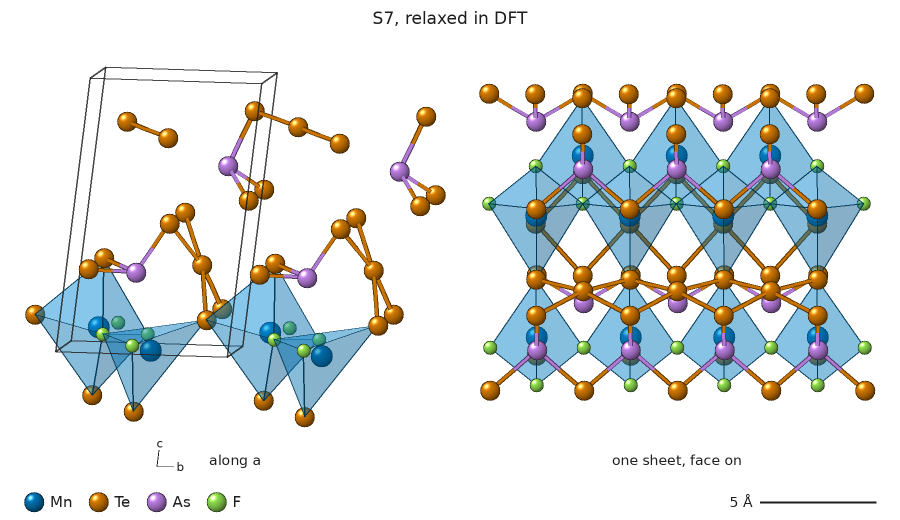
S7, relaxed in DFT, seen along a (left) and as one sheet, face on (right), with its conventional cell outlined. Polyhedra are drawn round Mn.

Volume 27.65 Å³/atom. Energy +15.9 meV/atom above DFT's lowest, where the learned potential had +13.6 above its own lowest of these.
On the final k-mesh, 6×3×2, the largest force is 0.067 eV/Å.
The gap is 0.20 eV, and the smallest direct one 0.53 eV.
The valence top lies at X in the up spin, and is, by the weights at the k-mesh's own edge, 66% Te p, 14% Mn d, 9% As p and 5% As s. Its inverse masses along x, y and z are 1.42, 3.01 and 1.19 per electron mass.
The conduction bottom lies at V in the down spin, and is, by the weights at the k-mesh's own edge, 47% Te p, 29% As p, 8% Te s, 6% Mn d and 4% Te d. Its inverse masses along x, y and z are 10.87, 7.00 and 1.04 per electron mass.
The net moment's size is 10.00 μB for the 14 atoms, with F 0.09 and Mn 4.36 in the atoms' spheres.
The relaxation and the bands in r²SCAN+rVV10 took 12.76 CPU core-hours.
The bands nearest the valence top, in eV from it, for the up spin:
Γ: -1.89 -1.72 -1.26 -1.08 -0.69 -0.56 -0.42 -0.22 1.11 1.15 1.24 1.47 1.79 1.83 2.04 2.09
X: -2.07 -1.47 -1.11 -1.10 -0.79 -0.69 -0.51 0.00 0.86 1.20 1.38 1.40 1.74 1.75 1.97 2.10
Y: -1.46 -1.32 -1.02 -0.93 -0.65 -0.57 -0.47 -0.32 0.35 0.49 0.90 1.36 1.49 1.78 1.83 2.17
Z: -1.92 -1.75 -1.69 -1.41 -1.32 -1.09 -1.06 -0.66 0.71 0.89 1.25 1.78 1.92 2.29 2.65 2.89
R: -1.94 -1.80 -1.69 -1.41 -1.35 -1.09 -1.07 -0.65 0.73 0.85 1.24 1.77 1.95 2.32 2.65 2.92
T: -2.00 -1.84 -1.61 -1.45 -1.35 -1.22 -0.92 -0.57 0.65 0.77 1.31 1.68 1.96 2.46 2.66 3.00
U: -2.00 -1.80 -1.58 -1.45 -1.37 -1.22 -0.92 -0.57 0.63 0.78 1.31 1.70 1.96 2.45 2.65 2.97
V: -1.66 -1.09 -1.02 -0.99 -0.71 -0.56 -0.49 -0.27 0.28 0.46 0.87 1.20 1.45 1.84 1.88 2.25
0.25 of the way from Γ to X: -1.91 -1.69 -1.22 -1.08 -0.69 -0.64 -0.42 -0.17 1.06 1.17 1.26 1.46 1.79 1.82 2.02 2.10
0.5 of the way from Γ to X: -1.97 -1.60 -1.14 -1.09 -0.76 -0.69 -0.45 -0.08 0.98 1.19 1.31 1.44 1.77 1.80 2.00 2.10
0.75 of the way from Γ to X: -2.04 -1.51 -1.10 -1.09 -0.81 -0.69 -0.49 -0.02 0.90 1.20 1.36 1.41 1.75 1.77 1.98 2.10
0.25 of the way from Y to Γ: -1.58 -1.25 -1.04 -0.96 -0.82 -0.66 -0.58 -0.14 0.47 0.64 1.00 1.39 1.45 1.82 1.86 2.11
0.5 of the way from Y to Γ: -1.73 -1.33 -1.14 -1.01 -0.86 -0.68 -0.57 -0.13 0.79 0.89 1.21 1.43 1.44 1.82 1.98 2.04
0.75 of the way from Y to Γ: -1.94 -1.55 -1.22 -1.06 -0.69 -0.67 -0.47 -0.18 1.02 1.10 1.25 1.46 1.65 1.79 2.06 2.07
0.25 of the way from Γ to Z: -1.72 -1.52 -1.33 -1.15 -0.90 -0.53 -0.40 -0.16 0.81 1.07 1.39 1.50 1.71 1.88 2.04 2.25
0.5 of the way from Γ to Z: -1.73 -1.57 -1.44 -1.27 -1.06 -0.87 -0.61 -0.43 0.79 0.96 1.38 1.64 1.85 1.99 2.25 2.70
0.75 of the way from Γ to Z: -1.88 -1.72 -1.55 -1.40 -1.26 -1.13 -0.95 -0.61 0.84 1.01 1.47 1.57 1.88 2.11 2.51 2.82
0.25 of the way from R to Γ: -1.88 -1.74 -1.55 -1.41 -1.27 -1.13 -0.96 -0.61 0.86 0.99 1.45 1.57 1.88 2.13 2.53 2.81
0.5 of the way from R to Γ: -1.74 -1.56 -1.42 -1.27 -1.05 -0.86 -0.62 -0.42 0.79 0.97 1.37 1.64 1.85 1.97 2.24 2.71
0.75 of the way from R to Γ: -1.72 -1.51 -1.32 -1.15 -0.90 -0.52 -0.40 -0.15 0.81 1.07 1.40 1.50 1.70 1.88 2.03 2.23
0.25 of the way from Γ to T: -1.72 -1.56 -1.24 -1.18 -0.86 -0.52 -0.44 -0.16 0.82 1.04 1.43 1.52 1.66 1.90 2.04 2.23
0.5 of the way from Γ to T: -1.79 -1.59 -1.41 -1.16 -1.04 -0.88 -0.67 -0.39 0.87 0.89 1.35 1.66 1.75 1.98 2.35 2.65
0.75 of the way from Γ to T: -1.98 -1.68 -1.62 -1.46 -1.20 -1.09 -0.94 -0.61 0.84 1.01 1.35 1.63 1.95 2.15 2.50 2.80
0.25 of the way from U to Γ: -1.97 -1.68 -1.60 -1.45 -1.19 -1.09 -0.94 -0.60 0.82 1.02 1.36 1.64 1.95 2.14 2.47 2.79
0.5 of the way from U to Γ: -1.79 -1.61 -1.42 -1.15 -1.07 -0.86 -0.66 -0.40 0.87 0.89 1.36 1.66 1.78 1.99 2.34 2.64
0.75 of the way from U to Γ: -1.72 -1.57 -1.24 -1.19 -0.86 -0.53 -0.44 -0.17 0.82 1.04 1.42 1.53 1.66 1.90 2.05 2.24
0.25 of the way from Γ to V: -1.94 -1.62 -1.23 -1.07 -0.68 -0.64 -0.38 -0.26 1.04 1.09 1.23 1.42 1.69 1.84 2.05 2.06
0.5 of the way from Γ to V: -1.70 -1.47 -1.16 -1.03 -0.74 -0.65 -0.43 -0.29 0.81 0.87 1.14 1.32 1.50 1.96 1.98 2.00
0.75 of the way from Γ to V: -1.59 -1.20 -1.07 -1.01 -0.79 -0.59 -0.48 -0.29 0.48 0.59 0.96 1.24 1.45 1.88 1.92 2.15
The bands nearest the valence top, in eV from it, for the down spin:
Γ: -2.41 -1.76 -1.35 -1.19 -1.16 -0.77 -0.49 -0.34 0.97 1.07 1.15 1.32 1.57 1.68 1.95 2.00
X: -2.14 -1.55 -1.46 -1.20 -1.12 -0.75 -0.62 -0.41 0.80 1.15 1.25 1.34 1.65 1.80 1.90 2.02
Y: -1.89 -1.65 -1.11 -1.08 -0.98 -0.63 -0.52 -0.48 0.32 0.47 0.82 1.24 1.34 1.54 1.76 2.01
Z: -2.38 -2.17 -2.10 -1.76 -1.70 -1.62 -1.30 -0.87 0.53 0.70 1.17 1.56 1.75 1.95 2.11 2.16
R: -2.38 -2.17 -2.12 -1.80 -1.72 -1.62 -1.32 -0.85 0.54 0.67 1.17 1.56 1.74 1.95 2.12 2.17
T: -2.40 -2.20 -2.09 -1.86 -1.81 -1.50 -1.26 -0.89 0.55 0.63 1.16 1.59 1.78 1.93 2.14 2.18
U: -2.40 -2.19 -2.08 -1.85 -1.76 -1.49 -1.25 -0.89 0.53 0.64 1.16 1.60 1.78 1.93 2.14 2.18
V: -1.95 -1.58 -1.15 -1.04 -0.78 -0.67 -0.55 -0.33 0.20 0.49 0.80 1.01 1.31 1.50 1.72 2.07
0.25 of the way from Γ to X: -2.35 -1.77 -1.33 -1.17 -1.16 -0.76 -0.54 -0.33 0.93 1.09 1.17 1.33 1.60 1.68 1.94 2.02
0.5 of the way from Γ to X: -2.24 -1.75 -1.32 -1.18 -1.13 -0.76 -0.61 -0.35 0.87 1.12 1.20 1.34 1.67 1.69 1.92 2.04
0.75 of the way from Γ to X: -2.16 -1.65 -1.38 -1.20 -1.11 -0.75 -0.63 -0.39 0.82 1.14 1.23 1.34 1.66 1.77 1.91 2.03
0.25 of the way from Y to Γ: -1.79 -1.60 -1.19 -1.10 -0.97 -0.78 -0.66 -0.39 0.47 0.61 0.91 1.28 1.33 1.56 1.80 1.92
0.5 of the way from Y to Γ: -2.02 -1.47 -1.27 -1.19 -1.12 -0.77 -0.72 -0.36 0.73 0.85 1.09 1.34 1.38 1.60 1.83 1.89
0.75 of the way from Y to Γ: -2.33 -1.66 -1.33 -1.19 -1.15 -0.76 -0.61 -0.32 0.89 1.07 1.15 1.32 1.56 1.58 1.94 1.95
0.25 of the way from Γ to Z: -1.94 -1.63 -1.43 -1.26 -1.06 -0.92 -0.65 -0.23 0.74 1.03 1.30 1.44 1.47 1.77 1.87 1.92
0.5 of the way from Γ to Z: -2.06 -1.78 -1.60 -1.46 -1.26 -1.19 -0.88 -0.55 0.69 0.84 1.24 1.52 1.73 1.79 1.93 2.13
0.75 of the way from Γ to Z: -2.25 -2.09 -1.95 -1.78 -1.67 -1.35 -1.22 -0.88 0.69 0.86 1.34 1.46 1.63 1.95 2.00 2.17
0.25 of the way from R to Γ: -2.24 -2.09 -1.96 -1.79 -1.70 -1.37 -1.23 -0.87 0.70 0.84 1.34 1.46 1.63 1.95 2.00 2.17
0.5 of the way from R to Γ: -2.06 -1.79 -1.61 -1.45 -1.24 -1.18 -0.89 -0.54 0.69 0.85 1.24 1.53 1.70 1.79 1.93 2.13
0.75 of the way from R to Γ: -1.94 -1.63 -1.41 -1.25 -1.06 -0.92 -0.64 -0.23 0.74 1.04 1.32 1.43 1.46 1.77 1.87 1.92
0.25 of the way from Γ to T: -1.91 -1.67 -1.39 -1.23 -1.09 -0.89 -0.64 -0.25 0.74 1.02 1.34 1.39 1.48 1.76 1.87 1.94
0.5 of the way from Γ to T: -2.06 -1.80 -1.61 -1.42 -1.26 -1.21 -0.82 -0.48 0.70 0.79 1.24 1.52 1.62 1.78 1.99 2.08
0.75 of the way from Γ to T: -2.29 -2.13 -1.97 -1.81 -1.60 -1.43 -1.18 -0.81 0.69 0.87 1.18 1.50 1.67 1.93 2.10 2.18
0.25 of the way from U to Γ: -2.29 -2.13 -1.95 -1.81 -1.58 -1.40 -1.19 -0.81 0.68 0.88 1.19 1.51 1.66 1.94 2.10 2.17
0.5 of the way from U to Γ: -2.06 -1.81 -1.62 -1.41 -1.28 -1.22 -0.81 -0.50 0.71 0.78 1.26 1.51 1.66 1.78 1.98 2.08
0.75 of the way from U to Γ: -1.91 -1.68 -1.41 -1.24 -1.09 -0.89 -0.64 -0.25 0.75 1.01 1.36 1.38 1.48 1.76 1.88 1.94
0.25 of the way from Γ to V: -2.30 -1.73 -1.29 -1.20 -1.15 -0.75 -0.59 -0.35 0.91 1.03 1.13 1.29 1.59 1.66 1.91 1.94
0.5 of the way from Γ to V: -2.02 -1.60 -1.24 -1.16 -1.14 -0.72 -0.68 -0.37 0.70 0.87 1.05 1.22 1.42 1.66 1.83 1.93
0.75 of the way from Γ to V: -1.90 -1.57 -1.16 -1.13 -0.95 -0.69 -0.59 -0.37 0.39 0.61 0.89 1.10 1.33 1.53 1.75 2.04
The density of states per eV and atom, smeared by 0.1 eV, against the energy in eV from the valence top. An orbital's share counts only what lies in the atoms' spheres. Energies with no states are left out. Columns: total, F p, Mn d, As p, Te p, up, down.
-8.0: 0.10 0.07 0.01 0.00 0.00 0.09 0.01
-7.8: 0.23 0.16 0.01 0.00 0.00 0.06 0.18
-7.6: 0.38 0.26 0.02 0.00 0.00 0.19 0.19
-7.4: 0.12 0.08 0.01 0.00 0.00 0.05 0.07
-7.2: 0.14 0.10 0.01 0.00 0.00 0.04 0.10
-7.0: 0.29 0.19 0.02 0.00 0.00 0.15 0.14
-6.8: 0.42 0.27 0.04 0.00 0.00 0.40 0.02
-6.6: 0.38 0.25 0.03 0.00 0.01 0.32 0.06
-6.4: 0.58 0.38 0.03 0.00 0.01 0.26 0.31
-6.2: 0.54 0.38 0.02 0.00 0.01 0.12 0.42
-6.0: 0.50 0.35 0.01 0.00 0.01 0.12 0.39
-5.8: 0.24 0.13 0.00 0.01 0.02 0.06 0.18
-5.6: 0.24 0.06 0.00 0.02 0.05 0.10 0.14
-5.4: 0.42 0.02 0.00 0.04 0.13 0.22 0.20
-5.2: 0.33 0.02 0.01 0.03 0.10 0.17 0.16
-5.0: 0.43 0.01 0.01 0.04 0.13 0.26 0.17
-4.8: 0.54 0.01 0.02 0.05 0.16 0.28 0.26
-4.6: 0.72 0.02 0.04 0.07 0.22 0.41 0.31
-4.4: 0.75 0.02 0.06 0.07 0.22 0.43 0.33
-4.2: 0.67 0.01 0.08 0.06 0.19 0.39 0.28
-4.0: 0.87 0.01 0.15 0.08 0.23 0.52 0.35
-3.8: 0.81 0.01 0.20 0.07 0.20 0.49 0.33
-3.6: 0.89 0.01 0.37 0.05 0.16 0.65 0.24
-3.4: 1.15 0.02 0.52 0.07 0.18 0.83 0.32
-3.2: 1.08 0.04 0.51 0.06 0.16 0.84 0.24
-3.0: 0.74 0.03 0.28 0.05 0.13 0.53 0.21
-2.8: 0.64 0.02 0.12 0.05 0.17 0.35 0.29
-2.6: 0.73 0.02 0.11 0.06 0.22 0.41 0.32
-2.4: 0.66 0.02 0.09 0.05 0.20 0.37 0.28
-2.2: 0.64 0.02 0.09 0.04 0.20 0.33 0.31
-2.0: 0.57 0.01 0.08 0.03 0.18 0.31 0.26
-1.8: 0.67 0.01 0.06 0.03 0.24 0.32 0.35
-1.6: 0.73 0.02 0.07 0.03 0.26 0.38 0.35
-1.4: 0.66 0.01 0.06 0.02 0.24 0.37 0.28
-1.2: 0.70 0.01 0.05 0.02 0.28 0.38 0.33
-1.0: 0.62 0.01 0.04 0.02 0.25 0.36 0.26
-0.8: 0.58 0.01 0.03 0.01 0.25 0.29 0.30
-0.6: 0.57 0.01 0.03 0.01 0.25 0.38 0.19
-0.4: 0.31 0.00 0.02 0.01 0.13 0.18 0.13
-0.2: 0.13 0.00 0.01 0.00 0.06 0.10 0.03
0.0: 0.02 0.00 0.00 0.00 0.01 0.02 0.00
0.4: 0.03 0.00 0.00 0.00 0.01 0.01 0.03
0.6: 0.28 0.00 0.01 0.03 0.08 0.10 0.18
0.8: 0.50 0.00 0.02 0.05 0.16 0.23 0.28
1.0: 0.47 0.00 0.02 0.05 0.16 0.25 0.22
1.2: 0.48 0.00 0.02 0.05 0.16 0.22 0.26
1.4: 0.59 0.00 0.04 0.06 0.20 0.28 0.31
1.6: 0.60 0.00 0.06 0.06 0.18 0.24 0.36
1.8: 0.74 0.00 0.10 0.09 0.21 0.33 0.41
2.0: 0.95 0.01 0.23 0.10 0.22 0.37 0.58
2.2: 1.01 0.01 0.39 0.08 0.17 0.28 0.74
2.4: 0.91 0.01 0.39 0.07 0.14 0.22 0.70
2.6: 0.87 0.01 0.39 0.07 0.13 0.18 0.69
2.8: 0.95 0.01 0.34 0.10 0.18 0.30 0.65
3.0: 0.84 0.01 0.23 0.12 0.18 0.30 0.54
3.2: 0.59 0.01 0.18 0.08 0.11 0.18 0.40
3.4: 0.58 0.01 0.19 0.07 0.10 0.18 0.41
3.6: 0.36 0.01 0.11 0.04 0.06 0.09 0.26
3.8: 0.23 0.01 0.03 0.02 0.04 0.09 0.14
4.0: 0.18 0.01 0.00 0.01 0.02 0.15 0.03
4.2: 0.22 0.00 0.01 0.01 0.02 0.15 0.07

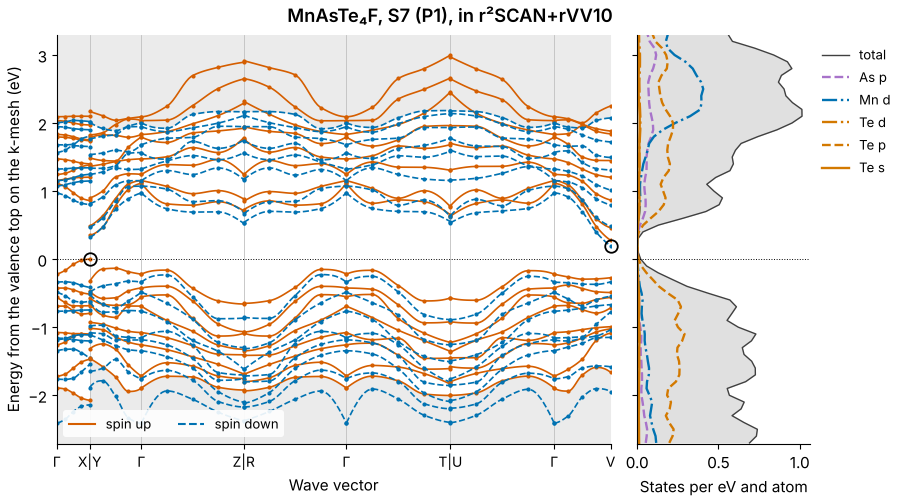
Bands and density of states of S7, in its cell of 14 atoms. The gap is 0.20 eV and indirect. The valence top lies at X with most weight on Te p, and the conduction bottom at V with most on Te p. Dots are calculated levels and lines join them in order of energy; only 16 bands round the valence top were kept for each spin, and any others lie in the grey areas. Rings mark the band edges.
